# The electronic structure of Li4Fe2SnBr14, state by state

The nominal charges in Li4Fe2SnBr14 are Li +1, Fe +3, Sn +4 and Br -1. A search with a learned interatomic potential found its low states, of which a few were chosen to stand for the rest. The states were relaxed in DFT (VASP 6.6.1, r²SCAN+rVV10, PAW, a cutoff of 600 eV, no spin-orbit coupling and no U), keeping their symmetry. They were picked by the potential's energies, as the lowest states of the close polymorphs and of some unlike ones, with samples of the orderings, so some low states are left out. The relaxations used a coarser k-mesh than the final energies and bands. Spins started parallel, so other magnetic orders weren't tried here. A structure is given by its space group, its conventional cell in Å and degrees, and one atom of each site, with its Wyckoff position and fractional coordinates. Wave vectors and meshes refer to the primitive cell that was calculated, which isn't always the one printed. An atom's neighbours are those within 1.2 times the distance of its nearest, with each distance scaled by the two atoms' covalent radii, and any within the sum of those radii.

F1-1, one ordering of polymorph F1, has 21 atoms in the cell that was calculated.
Its relaxation, from the learned potential's structure, with the volume in Å³/atom, the pressure in GPa, the largest force in eV/Å and the energy in meV/atom above the last step's:
25.220 +0.92 0.268 +1.77
25.728 +0.39 0.240 +0.96
25.720 +0.03 0.043 +0.09
25.670 +0.04 0.059 +0.10
25.703 +0.05 0.018 0.00
Relaxed:
P-1; a 6.524, b 7.293, c 11.806, α 88.6, β 74.0, γ 90.0
Li 2i 0.574 0.146 0.353
Li 2i 0.144 0.288 0.213
Fe 2i 0.291 0.583 0.919
Sn 1b 0.000 0.000 0.500
Br 2i 0.199 0.313 0.431
Br 2i 0.361 0.601 0.131
Br 2i 0.235 0.531 0.725
Br 2i 0.639 0.176 0.570
Br 2i 0.055 0.032 0.711
Br 2i 0.471 0.879 0.864
Br 2i 0.075 0.270 0.998
Li has 6 Br at 2.67–2.74 Å; Fe has 6 Br at 2.44–2.69 Å; Sn has 6 Br at 2.61–2.63 Å.
By those neighbours, the Li polyhedra share edges with one another and form chains; the Fe polyhedra share edges with one another and form chains; no two Sn share an anion. All the bonds between cations and anions together form sheets.

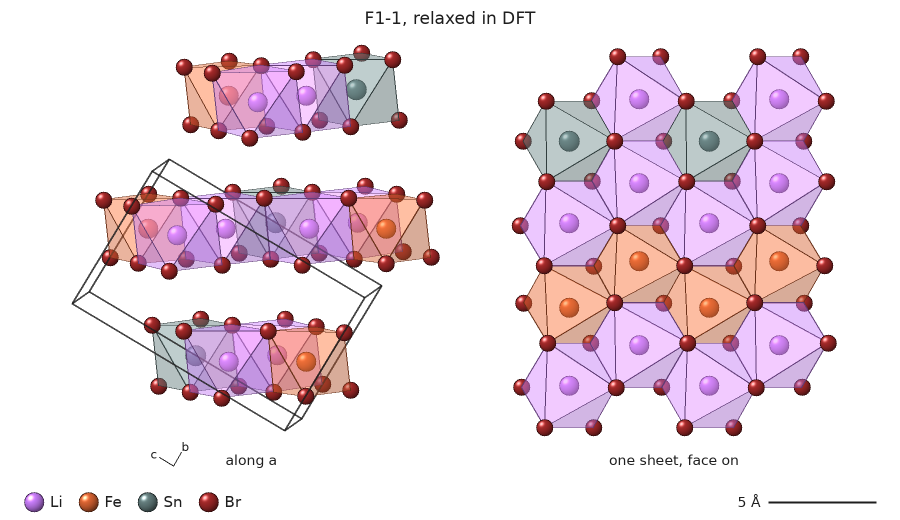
F1-1, relaxed in DFT, seen along a (left) and as one sheet, face on (right), with its conventional cell outlined. Polyhedra are drawn round Li, Fe and Sn.

Volume 25.70 Å³/atom. Energy 0.0 meV/atom above DFT's lowest, where the learned potential had 0.0 above its own lowest of these.
On the final k-mesh, 4×3×2, the largest force is 0.015 eV/Å.
The gap is 1.24 eV, and the smallest direct one 1.40 eV.
The valence top lies at U_2 in the up spin, and is, by the weights at the k-mesh's own edge, 80% Br p and 19% Fe d. Its inverse masses along x, y and z are 0.34, 0.09 and 0.85 per electron mass.
The conduction bottom lies at Γ in the down spin, and is, by the weights at the k-mesh's own edge, 93% Fe d and 6% Br p. Its inverse masses along x, y and z are 0.45, 0.13 and 0.08 per electron mass.
The net moment's size is 10.00 μB for the 21 atoms, with Fe 3.89 and Br 0.01 to 0.19 in the atoms' spheres.
The relaxation and the bands in r²SCAN+rVV10 took 25.72 CPU core-hours.
The bands nearest the valence top, in eV from it, for the up spin:
Γ: -0.47 -0.42 -0.37 -0.35 -0.30 -0.15 -0.13 -0.06 2.32 5.59 5.78 5.96 6.24 6.32 7.39 7.51
X: -0.59 -0.52 -0.47 -0.45 -0.42 -0.30 -0.12 -0.10 2.41 5.76 6.06 6.11 6.31 6.54 7.25 7.53
Y: -0.53 -0.50 -0.46 -0.45 -0.28 -0.28 -0.10 -0.08 2.31 5.72 5.91 6.02 6.23 6.42 7.03 7.29
Z: -0.51 -0.44 -0.42 -0.37 -0.33 -0.19 -0.09 -0.05 2.39 5.79 5.93 5.96 6.22 6.38 7.05 7.37
R_2: -0.69 -0.59 -0.52 -0.48 -0.27 -0.26 -0.10 -0.09 2.37 5.87 6.08 6.12 6.20 6.40 7.50 7.55
T_2: -0.53 -0.51 -0.46 -0.43 -0.28 -0.21 -0.09 -0.08 2.30 5.78 5.95 6.05 6.11 6.44 7.24 7.33
U_2: -0.50 -0.50 -0.43 -0.40 -0.37 -0.24 -0.11 0.01 2.41 5.70 5.93 6.21 6.30 6.50 7.47 7.49
V_2: -0.58 -0.57 -0.53 -0.43 -0.30 -0.30 -0.14 -0.08 2.35 5.79 5.94 6.20 6.28 6.47 7.25 7.67
0.5 of the way from Γ to X: -0.54 -0.51 -0.42 -0.39 -0.34 -0.25 -0.11 -0.07 2.38 5.75 5.87 6.03 6.22 6.39 7.30 7.54
0.5 of the way from Y to Γ: -0.54 -0.53 -0.38 -0.37 -0.30 -0.24 -0.10 -0.05 2.34 5.78 5.87 6.02 6.21 6.33 7.23 7.30
0.5 of the way from Γ to Z: -0.52 -0.43 -0.40 -0.35 -0.34 -0.18 -0.10 -0.05 2.36 5.67 5.84 6.01 6.20 6.34 7.22 7.42
0.5 of the way from R_2 to Γ: -0.64 -0.49 -0.49 -0.35 -0.32 -0.26 -0.14 -0.02 2.36 5.87 6.04 6.05 6.22 6.25 7.41 7.43
0.5 of the way from Γ to T_2: -0.54 -0.53 -0.36 -0.35 -0.29 -0.24 -0.09 -0.01 2.33 5.82 5.85 6.07 6.14 6.32 7.24 7.37
0.5 of the way from U_2 to Γ: -0.53 -0.47 -0.41 -0.39 -0.33 -0.28 -0.11 -0.03 2.39 5.79 5.87 6.07 6.20 6.36 7.42 7.55
0.5 of the way from Γ to V_2: -0.61 -0.52 -0.45 -0.41 -0.31 -0.27 -0.15 -0.05 2.37 5.82 5.96 6.09 6.30 6.35 7.34 7.37
The bands nearest the valence top, in eV from it, for the down spin:
Γ: -0.56 -0.56 -0.49 -0.47 -0.39 -0.28 -0.27 -0.15 1.25 1.32 1.35 1.44 1.45 1.48 1.97 2.13
X: -0.77 -0.74 -0.66 -0.55 -0.55 -0.39 -0.35 -0.35 1.28 1.29 1.34 1.42 1.46 1.54 1.92 2.08
Y: -0.69 -0.60 -0.58 -0.52 -0.39 -0.36 -0.34 -0.32 1.27 1.32 1.39 1.41 1.43 1.47 1.99 2.03
Z: -0.69 -0.62 -0.49 -0.44 -0.44 -0.33 -0.27 -0.18 1.26 1.32 1.34 1.44 1.44 1.50 1.96 2.14
R_2: -0.79 -0.70 -0.67 -0.63 -0.47 -0.44 -0.39 -0.36 1.28 1.31 1.41 1.43 1.44 1.46 1.95 1.99
T_2: -0.75 -0.63 -0.57 -0.50 -0.45 -0.39 -0.34 -0.28 1.27 1.31 1.39 1.41 1.43 1.46 2.00 2.03
U_2: -0.73 -0.70 -0.58 -0.52 -0.46 -0.37 -0.33 -0.25 1.27 1.30 1.34 1.42 1.46 1.50 1.94 2.08
V_2: -0.81 -0.77 -0.70 -0.56 -0.48 -0.43 -0.38 -0.36 1.28 1.31 1.40 1.42 1.44 1.47 1.94 2.00
0.5 of the way from Γ to X: -0.66 -0.60 -0.59 -0.53 -0.51 -0.36 -0.29 -0.27 1.27 1.32 1.33 1.43 1.46 1.52 1.95 2.09
0.5 of the way from Y to Γ: -0.68 -0.59 -0.57 -0.51 -0.45 -0.41 -0.24 -0.19 1.29 1.32 1.36 1.40 1.46 1.46 1.98 2.08
0.5 of the way from Γ to Z: -0.62 -0.60 -0.49 -0.44 -0.44 -0.33 -0.26 -0.17 1.26 1.32 1.35 1.44 1.44 1.49 1.96 2.14
0.5 of the way from R_2 to Γ: -0.72 -0.68 -0.60 -0.58 -0.55 -0.44 -0.34 -0.21 1.29 1.34 1.37 1.38 1.45 1.49 1.96 2.06
0.5 of the way from Γ to T_2: -0.66 -0.65 -0.58 -0.55 -0.42 -0.40 -0.23 -0.20 1.30 1.32 1.35 1.40 1.46 1.46 1.98 2.08
0.5 of the way from U_2 to Γ: -0.65 -0.63 -0.61 -0.55 -0.52 -0.34 -0.31 -0.24 1.27 1.32 1.33 1.43 1.46 1.50 1.96 2.08
0.5 of the way from Γ to V_2: -0.79 -0.63 -0.61 -0.53 -0.51 -0.42 -0.34 -0.27 1.28 1.34 1.39 1.41 1.45 1.48 1.97 2.02
The density of states per eV and atom, smeared by 0.1 eV, against the energy in eV from the valence top. An orbital's share counts only what lies in the atoms' spheres. Energies with no states are left out. Columns: total, Fe d, Br p, Br d, Sn s, Sn p, up, down.
-6.8: 0.21 0.00 0.04 0.00 0.06 0.00 0.11 0.10
-6.6: 0.25 0.00 0.05 0.00 0.07 0.00 0.12 0.13
-6.4: 0.01 0.00 0.00 0.00 0.00 0.00 0.00 0.00
-5.2: 0.06 0.05 0.01 0.00 0.00 0.00 0.06 0.00
-5.0: 0.75 0.54 0.08 0.00 0.00 0.00 0.75 0.00
-4.8: 1.01 0.77 0.08 0.00 0.00 0.00 1.01 0.00
-4.6: 0.53 0.43 0.03 0.00 0.00 0.00 0.53 0.00
-4.4: 0.04 0.02 0.01 0.00 0.00 0.00 0.04 0.00
-4.2: 0.20 0.03 0.07 0.00 0.00 0.00 0.14 0.06
-4.0: 0.31 0.02 0.12 0.00 0.00 0.00 0.14 0.17
-3.8: 0.46 0.02 0.18 0.00 0.00 0.01 0.22 0.24
-3.6: 0.80 0.01 0.34 0.00 0.00 0.07 0.37 0.43
-3.4: 0.62 0.01 0.27 0.00 0.00 0.05 0.33 0.30
-3.2: 0.53 0.01 0.24 0.00 0.00 0.01 0.26 0.27
-3.0: 0.76 0.03 0.35 0.00 0.00 0.01 0.28 0.48
-2.8: 0.86 0.04 0.40 0.00 0.00 0.00 0.33 0.54
-2.6: 0.93 0.06 0.43 0.00 0.00 0.00 0.47 0.46
-2.4: 0.78 0.07 0.36 0.00 0.00 0.00 0.29 0.49
-2.2: 0.90 0.07 0.43 0.00 0.00 0.00 0.43 0.47
-2.0: 0.89 0.05 0.45 0.00 0.00 0.00 0.45 0.44
-1.8: 0.92 0.04 0.49 0.00 0.00 0.00 0.48 0.44
-1.6: 1.18 0.04 0.65 0.00 0.00 0.00 0.56 0.62
-1.4: 1.33 0.03 0.75 0.00 0.00 0.00 0.64 0.69
-1.2: 1.26 0.03 0.74 0.00 0.00 0.00 0.59 0.67
-1.0: 1.38 0.03 0.83 0.00 0.00 0.00 0.70 0.68
-0.8: 1.42 0.02 0.88 0.00 0.00 0.00 0.76 0.66
-0.6: 1.52 0.02 0.97 0.00 0.00 0.00 0.80 0.72
-0.4: 1.37 0.04 0.88 0.00 0.00 0.00 0.72 0.65
-0.2: 0.79 0.07 0.49 0.00 0.00 0.00 0.51 0.28
0.0: 0.28 0.04 0.17 0.00 0.00 0.00 0.26 0.02
0.2: 0.01 0.00 0.01 0.00 0.00 0.00 0.01 0.00
1.0: 0.01 0.00 0.00 0.00 0.00 0.00 0.00 0.01
1.2: 0.31 0.24 0.02 0.00 0.00 0.00 0.00 0.31
1.4: 0.90 0.70 0.07 0.00 0.00 0.00 0.00 0.90
1.6: 0.21 0.16 0.02 0.00 0.00 0.00 0.00 0.21
1.8: 0.07 0.04 0.01 0.00 0.00 0.00 0.00 0.07
2.0: 0.36 0.22 0.08 0.00 0.00 0.00 0.00 0.36
2.2: 0.52 0.26 0.14 0.00 0.02 0.00 0.06 0.47
2.4: 0.46 0.07 0.18 0.01 0.07 0.00 0.17 0.29
2.6: 0.04 0.00 0.02 0.00 0.01 0.00 0.01 0.02
5.6: 0.04 0.00 0.01 0.00 0.00 0.00 0.04 0.00
5.8: 0.28 0.00 0.04 0.02 0.00 0.03 0.24 0.04
6.0: 0.50 0.00 0.07 0.03 0.00 0.10 0.30 0.21
6.2: 0.69 0.00 0.10 0.04 0.00 0.18 0.38 0.31
6.4: 0.37 0.00 0.06 0.02 0.00 0.11 0.22 0.15
6.6: 0.07 0.00 0.01 0.00 0.00 0.01 0.02 0.05
6.8: 0.18 0.00 0.02 0.02 0.00 0.00 0.00 0.18
7.0: 0.20 0.00 0.02 0.02 0.00 0.00 0.02 0.17
7.2: 0.21 0.00 0.02 0.01 0.00 0.00 0.11 0.10
7.4: 0.37 0.00 0.02 0.03 0.00 0.01 0.25 0.12
7.6: 0.53 0.00 0.03 0.04 0.00 0.01 0.27 0.26
7.8: 0.58 0.00 0.04 0.05 0.00 0.01 0.32 0.26
8.0: 0.73 0.00 0.05 0.07 0.00 0.01 0.36 0.37
8.2: 0.70 0.00 0.05 0.07 0.00 0.01 0.33 0.37
8.4: 0.83 0.00 0.06 0.09 0.00 0.02 0.44 0.39
8.6: 0.85 0.00 0.06 0.10 0.00 0.02 0.41 0.44

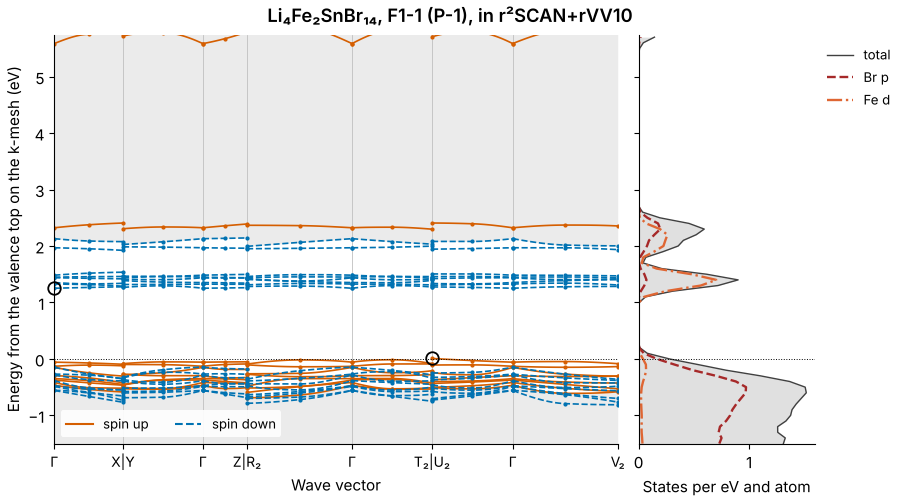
Bands and density of states of F1-1, in its cell of 21 atoms. The gap is 1.24 eV and indirect. The valence top lies at U₂ with most weight on Br p, and the conduction bottom at Γ with most on Fe d. Dots are calculated levels and lines join them in order of energy; only 16 bands round the valence top were kept for each spin, and any others lie in the grey areas. Rings mark the band edges.

F1-3, an ordering of polymorph F1, has 42 atoms in the cell that was calculated.
Relaxed:
P1; a 9.784, b 9.787, c 11.821, α 99.5, β 101.8, γ 95.9
Li 0.940 0.865 0.074
Li 0.796 0.576 0.217
Li 0.348 0.714 0.639
Li 0.721 0.935 0.784
Li 0.423 0.352 0.071
Li 0.277 0.067 0.206
Li 0.008 0.509 0.501
Li 0.857 0.208 0.647
Fe 0.127 0.782 0.350
Fe 0.497 0.986 0.512
Fe 0.066 0.133 0.935
Fe 0.191 0.423 0.774
Sn 0.576 0.645 0.931
Sn 0.644 0.287 0.355
Br 0.164 0.409 0.984
Br 0.189 0.798 0.156
Br 0.027 0.141 0.134
Br 0.059 0.525 0.290
Br 0.893 0.849 0.289
Br 0.402 0.736 0.426
Br 0.249 0.047 0.429
Br 0.258 0.436 0.587
Br 0.099 0.778 0.558
Br 0.615 0.656 0.720
Br 0.454 0.994 0.707
Br 0.472 0.375 0.857
Br 0.308 0.691 0.860
Br 0.317 0.089 0.994
Br 0.660 0.912 0.997
Br 0.690 0.294 0.147
Br 0.526 0.630 0.137
Br 0.548 0.016 0.293
Br 0.388 0.344 0.290
Br 0.898 0.231 0.430
Br 0.734 0.553 0.430
Br 0.742 0.938 0.563
Br 0.589 0.263 0.565
Br 0.124 0.164 0.722
Br 0.962 0.492 0.718
Br 0.983 0.883 0.857
Br 0.826 0.198 0.860
Br 0.829 0.584 0.998
Li has 6 Br at 2.61–2.81 Å; Fe has 6 Br at 2.41–2.83 Å; Sn has 6 Br at 2.59–2.70 Å.
By those neighbours, the Li polyhedra share edges with one another and form sheets; the Fe polyhedra share edges with one another and form isolated groups; no two Sn share an anion. All the bonds between cations and anions together form sheets.
Volume 25.75 Å³/atom. Energy +7.8 meV/atom above DFT's lowest, where the learned potential had +9.3 above its own lowest of these.
On the final k-mesh, 3×3×2, the largest force is 0.020 eV/Å.
The gap is 1.08 eV, and the smallest direct one 1.32 eV.
The valence top lies at k = (-0.333, 0.333, 0.500) in the calculated cell's axes in the up spin, and is, by the weights at the k-mesh's own edge, 78% Br p and 21% Fe d. Its inverse masses along x, y and z are 0.05, 0.05 and 0.39 per electron mass.
The conduction bottom lies at k = (-0.333, 0.333, 0.000) in the calculated cell's axes in the down spin, and is, by the weights at the k-mesh's own edge, 88% Fe d and 11% Br p. Its inverse masses along x, y and z are 0.04, 0.06 and 0.04 per electron mass.
The net moment's size is 20.00 μB for the 42 atoms, with Fe 3.88 to 3.90 and Br 0.01 to 0.21 in the atoms' spheres.
The relaxation and the bands in r²SCAN+rVV10 took 124.25 CPU core-hours.

F1-SQS, a special quasirandom structure of polymorph F1, has 42 atoms in the cell that was calculated.
Relaxed:
P1; a 9.824, b 9.927, c 12.012, α 98.8, β 101.6, γ 98.1
Li 0.877 0.423 0.039
Li 0.105 0.761 0.183
Li 0.441 0.726 0.819
Li 0.140 0.589 0.954
Li 0.333 0.923 0.084
Li 0.289 0.122 0.321
Li 0.531 0.287 0.207
Li 0.929 0.225 0.800
Fe 0.631 0.120 0.986
Fe 0.708 0.854 0.660
Fe 0.484 0.484 0.501
Fe 0.224 0.379 0.665
Sn 0.775 0.635 0.339
Sn 0.010 0.010 0.495
Br 0.053 0.748 0.430
Br 0.459 0.740 0.563
Br 0.121 0.513 0.148
Br 0.423 0.991 0.858
Br 0.170 0.603 0.705
Br 0.342 0.887 0.297
Br 0.275 0.099 0.574
Br 0.986 0.936 0.696
Br 0.500 0.557 0.290
Br 0.721 0.783 0.837
Br 0.797 0.707 0.150
Br 0.592 0.351 0.007
Br 0.876 0.141 0.989
Br 0.231 0.412 0.441
Br 0.550 0.266 0.435
Br 0.956 0.258 0.570
Br 0.624 0.046 0.162
Br 0.878 0.459 0.839
Br 0.666 0.084 0.681
Br 0.837 0.397 0.300
Br 0.767 0.602 0.562
Br 0.490 0.440 0.704
Br 0.008 0.063 0.295
Br 0.216 0.299 0.840
Br 0.284 0.185 0.132
Br 0.075 0.828 0.989
Br 0.410 0.677 0.004
Br 0.728 0.900 0.423
Li has 4 or 5 Br at 2.41–2.93 Å (uncounted ones from 2.97); Fe has 4 to 6 Br at 2.32–2.78 Å; Sn has 6 Br at 2.52–2.81 Å.
By those neighbours, the Li polyhedra share corners and edges with one another and form chains; the Fe polyhedra share edges with one another and form isolated groups; the Sn polyhedra share edges with one another and form isolated groups. All the bonds between cations and anions together form sheets.
Volume 26.57 Å³/atom. Energy +85.0 meV/atom above DFT's lowest, where the learned potential had +91.7 above its own lowest of these.
On the final k-mesh, 3×3×2, the largest force is 0.039 eV/Å.
The gap is 0.22 eV, and the smallest direct one 0.24 eV.
The valence top lies at k = (0.000, 0.000, 0.500) in the calculated cell's axes in the up spin, and is, by the weights at the k-mesh's own edge, 98% Br p. Its inverse masses along x, y and z are 0.20, 0.62 and 0.02 per electron mass.
The conduction bottom lies at k = (-0.333, 0.333, 0.500) in the calculated cell's axes in the down spin, and is, by the weights at the k-mesh's own edge, 84% Fe d and 12% Br p. Its inverse masses along x, y and z are 0.01, 0.04 and 0.01 per electron mass.
The net moment's size is 20.00 μB for the 42 atoms, with Fe 3.80 to 3.85 and Br 0.00 to 0.25 in the atoms' spheres.
The relaxation and the bands in r²SCAN+rVV10 took 69.75 CPU core-hours.

F2-1, one ordering of polymorph F2, has 42 atoms in the cell that was calculated.
Its relaxation, from the learned potential's structure, with the volume in Å³/atom, the pressure in GPa, the largest force in eV/Å and the energy in meV/atom above the last step's:
25.270 +0.94 0.266 +1.79
25.779 +0.42 0.246 +0.98
25.842 -0.09 0.224 +1.02
25.593 -0.37 0.419 +6.23
25.791 +0.07 0.039 0.00
Relaxed:
P-1; a 6.523, b 12.632, c 13.732, α 97.0, β 103.7, γ 95.0
Li 2i 0.296 0.251 0.675
Li 2i 0.989 0.750 0.892
Li 2i 0.559 0.749 0.033
Li 2i 0.725 0.250 0.535
Fe 2i 0.423 0.750 0.761
Fe 2i 0.160 0.251 0.403
Sn 2i 0.868 0.251 0.821
Br 2i 0.933 0.129 0.665
Br 2i 0.200 0.865 0.630
Br 2i 0.196 0.628 0.022
Br 2i 0.608 0.629 0.867
Br 2i 0.223 0.374 0.839
Br 2i 0.513 0.130 0.804
Br 2i 0.063 0.634 0.727
Br 2i 0.655 0.871 0.491
Br 2i 0.359 0.871 0.901
Br 2i 0.765 0.864 0.759
Br 2i 0.903 0.629 0.456
Br 2i 0.502 0.366 0.402
Br 2i 0.929 0.872 0.056
Br 2i 0.666 0.373 0.697
Li has 6 Br at 2.67–2.74 Å; Fe has 6 Br at 2.44–2.69 Å; Sn has 6 Br at 2.61–2.63 Å.
By those neighbours, the Li polyhedra share edges with one another and form chains; the Fe polyhedra share edges with one another and form chains; no two Sn share an anion. All the bonds between cations and anions together form sheets.

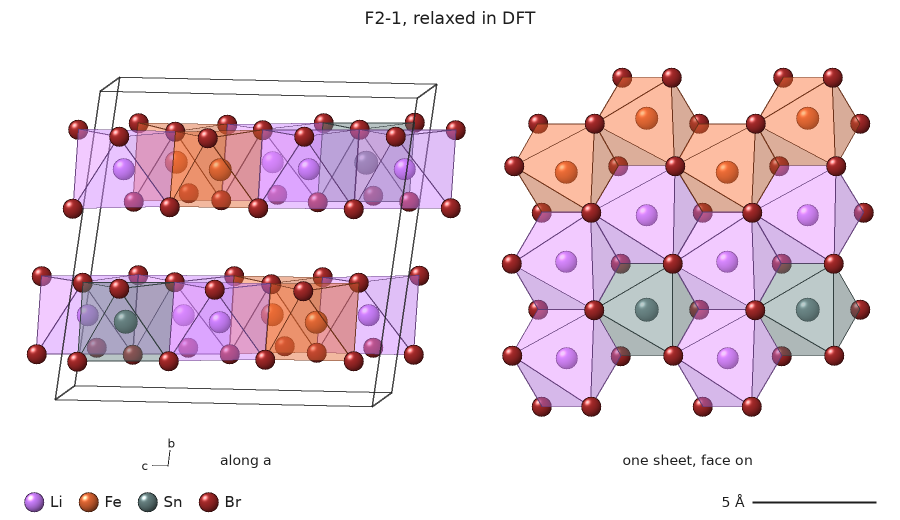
F2-1, relaxed in DFT, seen along a (left) and as one sheet, face on (right), with its conventional cell outlined. Polyhedra are drawn round Li, Fe and Sn.

Volume 25.79 Å³/atom. Energy +0.4 meV/atom above DFT's lowest, where the learned potential had +0.4 above its own lowest of these.
On the final k-mesh, 4×2×2, the largest force is 0.042 eV/Å.
The gap is 1.19 eV, and the smallest direct one 1.40 eV.
The valence top lies at k = (0.000, 0.000, 0.000) in the calculated cell's axes in the up spin, and is, by the weights at the k-mesh's own edge, 80% Br p and 19% Fe d. Its inverse masses along x, y and z are 0.22, 0.41 and 0.63 per electron mass.
The conduction bottom lies at k = (0.000, 0.000, 0.000) in the calculated cell's axes in the down spin, and is, by the weights at the k-mesh's own edge, 93% Fe d and 6% Br p. Its inverse masses along x, y and z are 0.46, 0.12 and 0.15 per electron mass.
The net moment's size is 20.00 μB for the 42 atoms, with Fe 3.89 and Br 0.01 to 0.19 in the atoms' spheres.
The relaxation and the bands in r²SCAN+rVV10 took 72.2 CPU core-hours.
The density of states per eV and atom, smeared by 0.1 eV, against the energy in eV from the valence top. An orbital's share counts only what lies in the atoms' spheres. Energies with no states are left out. Columns: total, Fe d, Br p, Br d, Sn s, Sn p, up, down.
-7.0: 0.02 0.00 0.00 0.00 0.01 0.00 0.01 0.01
-6.8: 0.33 0.00 0.06 0.00 0.09 0.00 0.17 0.16
-6.6: 0.13 0.00 0.02 0.00 0.03 0.00 0.06 0.07
-5.2: 0.18 0.13 0.02 0.00 0.00 0.00 0.18 0.00
-5.0: 0.91 0.65 0.09 0.00 0.00 0.00 0.91 0.00
-4.8: 0.99 0.77 0.07 0.00 0.00 0.00 0.99 0.00
-4.6: 0.29 0.24 0.02 0.00 0.00 0.00 0.29 0.00
-4.4: 0.06 0.01 0.02 0.00 0.00 0.00 0.05 0.01
-4.2: 0.24 0.03 0.09 0.00 0.00 0.00 0.15 0.10
-4.0: 0.33 0.02 0.12 0.00 0.00 0.00 0.15 0.17
-3.8: 0.55 0.02 0.23 0.00 0.00 0.03 0.26 0.29
-3.6: 0.86 0.01 0.37 0.00 0.00 0.08 0.41 0.45
-3.4: 0.49 0.01 0.22 0.00 0.00 0.04 0.27 0.22
-3.2: 0.58 0.02 0.27 0.00 0.00 0.01 0.27 0.32
-3.0: 0.82 0.03 0.38 0.00 0.00 0.00 0.28 0.55
-2.8: 0.92 0.05 0.42 0.00 0.00 0.00 0.40 0.52
-2.6: 0.85 0.06 0.39 0.00 0.00 0.00 0.41 0.44
-2.4: 0.82 0.08 0.38 0.00 0.00 0.00 0.31 0.50
-2.2: 0.88 0.07 0.43 0.00 0.00 0.00 0.42 0.46
-2.0: 0.87 0.04 0.45 0.00 0.00 0.00 0.46 0.41
-1.8: 1.00 0.03 0.53 0.00 0.00 0.00 0.51 0.49
-1.6: 1.19 0.03 0.66 0.00 0.00 0.00 0.56 0.63
-1.4: 1.36 0.03 0.78 0.00 0.00 0.00 0.63 0.72
-1.2: 1.36 0.03 0.80 0.00 0.00 0.00 0.66 0.70
-1.0: 1.39 0.03 0.85 0.00 0.00 0.00 0.75 0.65
-0.8: 1.44 0.02 0.90 0.00 0.00 0.00 0.74 0.70
-0.6: 1.44 0.03 0.93 0.00 0.00 0.00 0.78 0.67
-0.4: 1.25 0.05 0.81 0.00 0.00 0.00 0.65 0.60
-0.2: 0.66 0.07 0.40 0.00 0.00 0.00 0.49 0.17
0.0: 0.16 0.02 0.10 0.00 0.00 0.00 0.16 0.00
1.0: 0.02 0.02 0.00 0.00 0.00 0.00 0.00 0.02
1.2: 0.53 0.41 0.04 0.00 0.00 0.00 0.00 0.53
1.4: 0.80 0.63 0.07 0.00 0.00 0.00 0.00 0.80
1.6: 0.08 0.07 0.01 0.00 0.00 0.00 0.00 0.08
1.8: 0.13 0.09 0.03 0.00 0.00 0.00 0.00 0.13
2.0: 0.39 0.24 0.09 0.00 0.00 0.00 0.00 0.39
2.2: 0.57 0.24 0.17 0.01 0.04 0.00 0.10 0.46
2.4: 0.32 0.03 0.13 0.01 0.06 0.00 0.13 0.20
2.6: 0.01 0.00 0.01 0.00 0.00 0.00 0.00 0.01
5.6: 0.08 0.00 0.01 0.01 0.00 0.01 0.08 0.00
5.8: 0.35 0.00 0.05 0.02 0.00 0.05 0.28 0.07
6.0: 0.58 0.00 0.08 0.04 0.00 0.13 0.31 0.26
6.2: 0.66 0.00 0.10 0.04 0.00 0.18 0.36 0.30
6.4: 0.24 0.00 0.04 0.02 0.00 0.07 0.15 0.09
6.6: 0.09 0.00 0.01 0.01 0.00 0.00 0.01 0.08
6.8: 0.19 0.00 0.02 0.02 0.00 0.00 0.00 0.19
7.0: 0.16 0.00 0.02 0.01 0.00 0.00 0.02 0.14
7.2: 0.22 0.00 0.02 0.02 0.00 0.00 0.16 0.06
7.4: 0.44 0.00 0.03 0.03 0.00 0.01 0.27 0.17
7.6: 0.51 0.00 0.03 0.04 0.00 0.01 0.25 0.26
7.8: 0.60 0.00 0.04 0.05 0.00 0.01 0.34 0.26
8.0: 0.76 0.00 0.05 0.07 0.00 0.01 0.37 0.38
8.2: 0.79 0.00 0.05 0.08 0.00 0.01 0.38 0.41
8.4: 0.74 0.00 0.05 0.08 0.00 0.01 0.37 0.37
8.6: 0.70 0.00 0.05 0.08 0.00 0.01 0.34 0.36

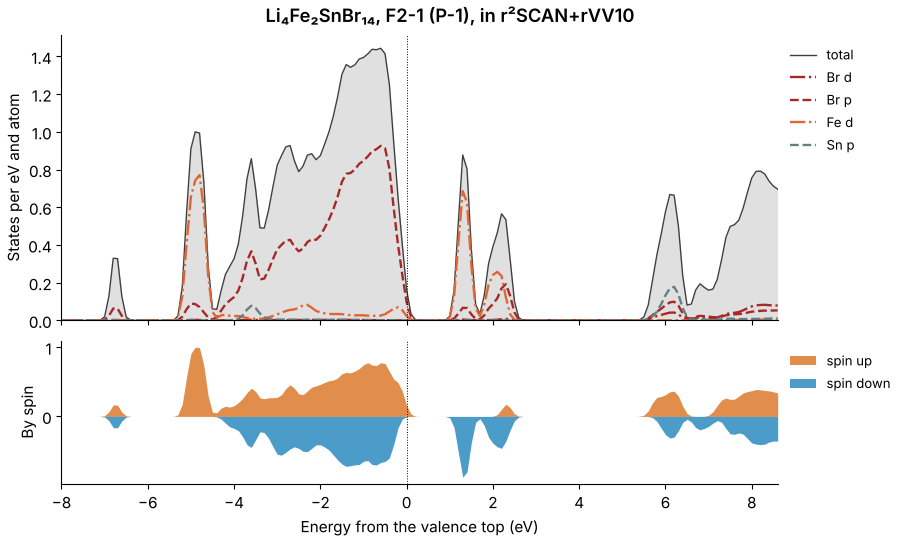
Density of states of F2-1, smeared by 0.1 eV. The gap on the k-mesh is 1.19 eV. The valence top has most weight on Br p, and the conduction bottom on Fe d. No bands along a path were calculated for this cell of 42 atoms.

F2-2, an ordering of polymorph F2, has 42 atoms in the cell that was calculated.
Relaxed:
P1; a 6.544, b 12.620, c 13.706, α 97.0, β 103.7, γ 95.2
Li 0.297 0.250 0.676
Li 0.414 0.750 0.748
Li 0.556 0.750 0.029
Li 0.726 0.251 0.536
Li 0.275 0.749 0.473
Li 0.442 0.247 0.968
Li 0.013 0.250 0.110
Li 0.702 0.749 0.327
Fe 0.161 0.250 0.405
Fe 0.979 0.748 0.874
Fe 0.834 0.751 0.590
Fe 0.580 0.251 0.242
Sn 0.868 0.250 0.823
Sn 0.130 0.749 0.180
Br 0.933 0.129 0.666
Br 0.181 0.866 0.624
Br 0.190 0.628 0.017
Br 0.652 0.635 0.876
Br 0.799 0.135 0.372
Br 0.225 0.372 0.840
Br 0.514 0.126 0.805
Br 0.394 0.371 0.133
Br 0.048 0.628 0.733
Br 0.641 0.873 0.488
Br 0.323 0.864 0.908
Br 0.786 0.869 0.767
Br 0.345 0.128 0.511
Br 0.805 0.370 0.980
Br 0.908 0.628 0.454
Br 0.504 0.366 0.403
Br 0.235 0.136 0.242
Br 0.641 0.128 0.102
Br 0.776 0.627 0.160
Br 0.927 0.870 0.050
Br 0.508 0.633 0.592
Br 0.061 0.872 0.332
Br 0.072 0.128 0.946
Br 0.939 0.366 0.275
Br 0.666 0.371 0.700
Br 0.100 0.372 0.545
Br 0.331 0.626 0.300
Br 0.483 0.870 0.195
Li has 6 Br at 2.62–2.82 Å; Fe has 6 Br at 2.44–2.83 Å; Sn has 6 Br at 2.60–2.68 Å.
By those neighbours, the Li polyhedra share edges with one another and form chains and sheets; the Fe polyhedra share edges with one another and form isolated groups and chains; no two Sn share an anion. All the bonds between cations and anions together form sheets.
Volume 25.78 Å³/atom. Energy +7.1 meV/atom above DFT's lowest, where the learned potential had +7.8 above its own lowest of these.
On the final k-mesh, 4×2×2, the largest force is 0.030 eV/Å.
The gap is 1.10 eV, and the smallest direct one 1.31 eV.
The valence top lies at k = (0.500, 0.000, 0.000) in the calculated cell's axes in the up spin, and is, by the weights at the k-mesh's own edge, 77% Br p and 22% Fe d. Its inverse masses along x, y and z are 0.17, -0.02 and 0.05 per electron mass.
The conduction bottom lies at k = (0.250, 0.000, 0.000) in the calculated cell's axes in the down spin, and is, by the weights at the k-mesh's own edge, 89% Fe d and 8% Br p. Its inverse masses along x, y and z are 0.05, 0.03 and 0.06 per electron mass.
The net moment's size is 20.00 μB for the 42 atoms, with Fe 3.88 and Br 0.01 to 0.21 in the atoms' spheres.
The relaxation and the bands in r²SCAN+rVV10 took 103.9 CPU core-hours.

F3-1, one ordering of polymorph F3, has 21 atoms in the cell that was calculated.
Its relaxation, from the learned potential's structure, with the volume in Å³/atom, the pressure in GPa, the largest force in eV/Å and the energy in meV/atom above the last step's:
25.309 +0.98 0.263 +2.08
25.818 +0.53 0.246 +1.13
25.868 -0.06 0.067 +0.15
25.945 +0.03 0.027 0.00
Relaxed:
C2/m; a 6.520, b 26.709, c 6.590, α 90.0, β 108.3, γ 90.0
Li 4h 0.000 0.074 0.500
Li 4h 0.000 0.357 0.500
Fe 4h 0.500 0.291 0.500
Sn 2d 0.500 0.000 0.500
Br 8j 0.739 0.070 0.743
Br 4i 0.750 0.000 0.260
Br 8j 0.271 0.352 0.257
Br 8j 0.751 0.282 0.271
Li has 6 Br at 2.68–2.73 Å; Fe has 6 Br at 2.44–2.68 Å; Sn has 6 Br at 2.60–2.64 Å.
By those neighbours, the Li polyhedra share edges with one another and form chains; the Fe polyhedra share edges with one another and form chains; no two Sn share an anion. All the bonds between cations and anions together form sheets.

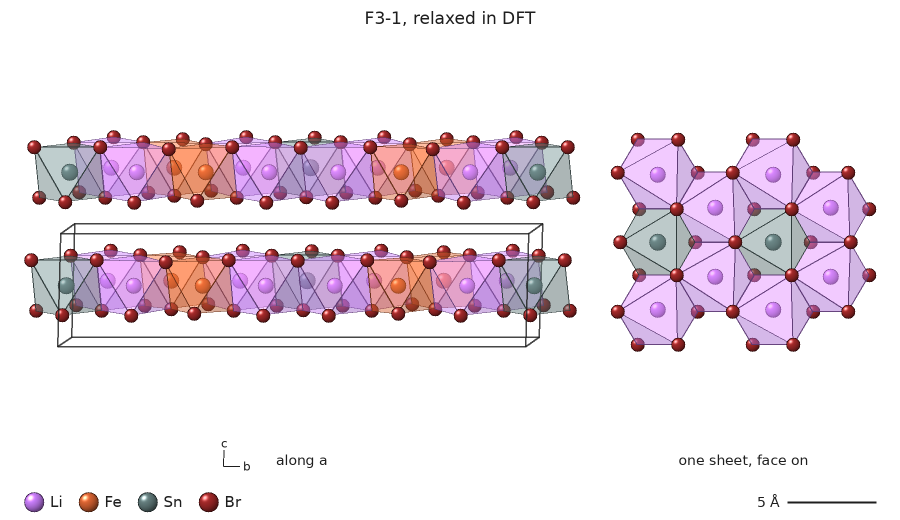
F3-1, relaxed in DFT, seen along a (left) and as one sheet, face on (right), with its conventional cell outlined. Polyhedra are drawn round Li, Fe and Sn.

Volume 25.95 Å³/atom. Energy +0.8 meV/atom above DFT's lowest, where the learned potential had +0.7 above its own lowest of these.
On the final k-mesh, 4×4×2, the largest force is 0.039 eV/Å.
The gap is 1.16 eV, and the smallest direct one 1.39 eV.
The valence top lies at Γ in the up spin, and is, by the weights at the k-mesh's own edge, 80% Br p and 19% Fe d. Its inverse masses along x, y and z are 0.49, 0.37 and 0.94 per electron mass.
The conduction bottom lies at Γ in the down spin, and is, by the weights at the k-mesh's own edge, 93% Fe d and 5% Br p. Its inverse masses along x, y and z are 0.47, 0.12 and 0.09 per electron mass.
The net moment's size is 10.00 μB for the 21 atoms, with Fe 3.89 and Br 0.00 to 0.20 in the atoms' spheres.
The relaxation and the bands in r²SCAN+rVV10 took 24.78 CPU core-hours.
The bands nearest the valence top, in eV from it, for the up spin:
Γ: -0.50 -0.46 -0.44 -0.42 -0.31 -0.31 -0.25 0.00 2.17 5.48 5.61 5.80 5.96 6.13 7.27 7.36
Y: -0.54 -0.52 -0.43 -0.36 -0.30 -0.30 -0.25 -0.03 2.21 5.52 5.56 5.87 6.09 6.09 6.82 7.18
M: -0.82 -0.78 -0.58 -0.55 -0.51 -0.41 -0.27 -0.12 2.38 5.85 5.98 6.14 6.36 6.51 7.26 7.50
A: -0.66 -0.62 -0.59 -0.53 -0.49 -0.43 -0.23 -0.14 2.39 5.71 5.95 6.12 6.29 6.60 7.30 7.67
L_2: -0.62 -0.62 -0.56 -0.52 -0.32 -0.30 -0.17 -0.17 2.06 5.43 5.65 5.78 6.21 6.28 7.00 7.23
V_2: -0.68 -0.62 -0.61 -0.56 -0.34 -0.31 -0.24 -0.21 2.35 5.80 6.02 6.10 6.22 6.52 7.11 7.71
0.5 of the way from Γ to Y: -0.57 -0.48 -0.46 -0.39 -0.31 -0.30 -0.25 -0.02 2.19 5.47 5.63 5.85 6.00 6.09 7.03 7.21
0.5 of the way from Y to M: -0.62 -0.59 -0.55 -0.52 -0.45 -0.36 -0.20 -0.18 2.31 5.76 5.90 5.96 6.14 6.26 7.20 7.34
0.5 of the way from M to A: -0.76 -0.64 -0.57 -0.56 -0.52 -0.42 -0.25 -0.13 2.38 5.78 5.96 6.13 6.33 6.56 7.26 7.60
0.5 of the way from A to Γ: -0.67 -0.63 -0.50 -0.48 -0.41 -0.38 -0.19 -0.16 2.31 5.71 5.80 5.97 6.15 6.24 7.32 7.53
0.5 of the way from L_2 to Γ: -0.62 -0.60 -0.50 -0.45 -0.37 -0.34 -0.22 -0.06 2.16 5.57 5.79 5.87 6.00 6.10 7.03 7.24
0.5 of the way from Γ to V_2: -0.62 -0.62 -0.51 -0.47 -0.40 -0.29 -0.25 -0.15 2.29 5.78 5.81 5.95 6.18 6.24 7.11 7.30
The bands nearest the valence top, in eV from it, for the down spin:
Γ: -0.65 -0.63 -0.62 -0.40 -0.40 -0.36 -0.33 -0.23 1.16 1.22 1.25 1.32 1.34 1.40 1.92 2.04
Y: -0.79 -0.74 -0.58 -0.51 -0.43 -0.34 -0.34 -0.22 1.17 1.20 1.25 1.31 1.36 1.39 1.92 2.06
M: -0.86 -0.81 -0.78 -0.73 -0.66 -0.56 -0.45 -0.43 1.19 1.23 1.24 1.33 1.35 1.47 1.81 1.94
A: -0.84 -0.80 -0.74 -0.73 -0.60 -0.54 -0.46 -0.46 1.19 1.22 1.25 1.33 1.36 1.46 1.83 1.93
L_2: -0.78 -0.73 -0.67 -0.62 -0.60 -0.49 -0.45 -0.44 1.17 1.17 1.28 1.29 1.36 1.36 1.94 1.95
V_2: -0.93 -0.81 -0.64 -0.62 -0.56 -0.55 -0.49 -0.39 1.25 1.25 1.30 1.30 1.37 1.38 1.86 1.87
0.5 of the way from Γ to Y: -0.74 -0.64 -0.51 -0.51 -0.46 -0.35 -0.33 -0.23 1.16 1.21 1.25 1.32 1.35 1.40 1.92 2.05
0.5 of the way from Y to M: -0.82 -0.76 -0.63 -0.58 -0.56 -0.54 -0.41 -0.40 1.18 1.22 1.24 1.33 1.36 1.43 1.87 2.00
0.5 of the way from M to A: -0.89 -0.77 -0.72 -0.68 -0.66 -0.60 -0.44 -0.44 1.19 1.22 1.24 1.33 1.36 1.47 1.82 1.93
0.5 of the way from A to Γ: -0.75 -0.70 -0.68 -0.66 -0.59 -0.52 -0.41 -0.36 1.17 1.23 1.23 1.34 1.37 1.41 1.88 1.98
0.5 of the way from L_2 to Γ: -0.81 -0.67 -0.65 -0.52 -0.46 -0.44 -0.41 -0.35 1.19 1.26 1.28 1.29 1.33 1.34 1.85 1.99
0.5 of the way from Γ to V_2: -0.78 -0.76 -0.67 -0.60 -0.53 -0.50 -0.36 -0.31 1.20 1.27 1.29 1.30 1.36 1.37 1.89 1.93
The density of states per eV and atom, smeared by 0.1 eV, against the energy in eV from the valence top. An orbital's share counts only what lies in the atoms' spheres. Energies with no states are left out. Columns: total, Fe d, Br p, Br d, Sn s, Sn p, up, down.
-7.0: 0.04 0.00 0.01 0.00 0.01 0.00 0.02 0.02
-6.8: 0.36 0.00 0.07 0.00 0.10 0.00 0.18 0.18
-6.6: 0.08 0.00 0.02 0.00 0.02 0.00 0.04 0.04
-5.4: 0.01 0.00 0.00 0.00 0.00 0.00 0.01 0.00
-5.2: 0.32 0.23 0.03 0.00 0.00 0.00 0.32 0.00
-5.0: 0.95 0.69 0.09 0.00 0.00 0.00 0.95 0.00
-4.8: 0.93 0.73 0.06 0.00 0.00 0.00 0.93 0.00
-4.6: 0.17 0.14 0.01 0.00 0.00 0.00 0.17 0.00
-4.4: 0.10 0.02 0.03 0.00 0.00 0.00 0.08 0.02
-4.2: 0.26 0.03 0.09 0.00 0.00 0.00 0.14 0.12
-4.0: 0.36 0.02 0.14 0.00 0.00 0.00 0.17 0.19
-3.8: 0.57 0.01 0.24 0.00 0.00 0.04 0.27 0.30
-3.6: 0.77 0.01 0.33 0.00 0.00 0.07 0.38 0.39
-3.4: 0.57 0.01 0.25 0.00 0.00 0.04 0.29 0.27
-3.2: 0.64 0.02 0.29 0.00 0.00 0.01 0.27 0.37
-3.0: 0.86 0.04 0.39 0.00 0.00 0.00 0.29 0.56
-2.8: 0.86 0.05 0.39 0.00 0.00 0.00 0.41 0.45
-2.6: 0.84 0.06 0.39 0.00 0.00 0.00 0.37 0.46
-2.4: 0.84 0.08 0.40 0.00 0.00 0.00 0.33 0.51
-2.2: 0.92 0.06 0.45 0.00 0.00 0.00 0.45 0.47
-2.0: 0.85 0.04 0.44 0.00 0.00 0.00 0.43 0.42
-1.8: 1.00 0.03 0.54 0.00 0.00 0.00 0.53 0.47
-1.6: 1.25 0.03 0.69 0.00 0.00 0.00 0.61 0.64
-1.4: 1.38 0.03 0.80 0.00 0.00 0.00 0.63 0.75
-1.2: 1.37 0.03 0.82 0.00 0.00 0.00 0.67 0.70
-1.0: 1.50 0.03 0.92 0.00 0.00 0.00 0.84 0.66
-0.8: 1.41 0.03 0.88 0.00 0.00 0.00 0.74 0.68
-0.6: 1.42 0.03 0.91 0.00 0.00 0.00 0.71 0.71
-0.4: 1.11 0.05 0.71 0.00 0.00 0.00 0.58 0.53
-0.2: 0.57 0.07 0.34 0.00 0.00 0.00 0.48 0.08
0.0: 0.09 0.01 0.05 0.00 0.00 0.00 0.09 0.00
1.0: 0.06 0.04 0.00 0.00 0.00 0.00 0.00 0.06
1.2: 0.69 0.54 0.05 0.00 0.00 0.00 0.00 0.69
1.4: 0.64 0.50 0.05 0.00 0.00 0.00 0.00 0.64
1.6: 0.05 0.04 0.01 0.00 0.00 0.00 0.00 0.05
1.8: 0.20 0.13 0.04 0.00 0.00 0.00 0.00 0.20
2.0: 0.46 0.25 0.11 0.00 0.01 0.00 0.02 0.43
2.2: 0.53 0.18 0.17 0.01 0.05 0.00 0.13 0.40
2.4: 0.22 0.02 0.09 0.00 0.04 0.00 0.08 0.14
2.6: 0.01 0.00 0.00 0.00 0.00 0.00 0.00 0.01
5.4: 0.03 0.00 0.00 0.00 0.00 0.00 0.03 0.00
5.6: 0.15 0.00 0.02 0.01 0.00 0.02 0.12 0.03
5.8: 0.42 0.00 0.06 0.03 0.00 0.08 0.29 0.13
6.0: 0.55 0.00 0.08 0.03 0.00 0.13 0.32 0.23
6.2: 0.53 0.00 0.08 0.03 0.00 0.14 0.30 0.23
6.4: 0.21 0.00 0.03 0.01 0.00 0.05 0.09 0.11
6.6: 0.19 0.00 0.03 0.01 0.00 0.02 0.04 0.15
6.8: 0.18 0.00 0.02 0.01 0.00 0.00 0.01 0.17
7.0: 0.16 0.00 0.01 0.01 0.00 0.00 0.06 0.09
7.2: 0.26 0.00 0.02 0.02 0.00 0.00 0.15 0.11
7.4: 0.40 0.00 0.03 0.03 0.00 0.01 0.24 0.16
7.6: 0.53 0.00 0.03 0.04 0.00 0.01 0.27 0.26
7.8: 0.73 0.00 0.05 0.07 0.00 0.01 0.41 0.32
8.0: 0.84 0.00 0.05 0.08 0.00 0.01 0.41 0.43
8.2: 0.90 0.01 0.06 0.09 0.00 0.01 0.45 0.45
8.4: 0.85 0.01 0.06 0.09 0.00 0.01 0.42 0.43

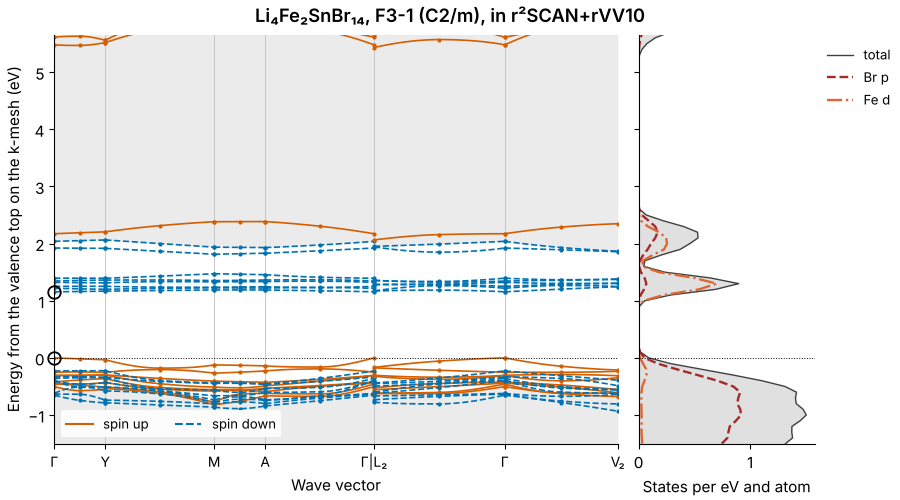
Bands and density of states of F3-1, in its cell of 21 atoms. The gap is 1.16 eV and between opposite spins. The valence top lies at Γ with most weight on Br p, and the conduction bottom at Γ with most on Fe d. Dots are calculated levels and lines join them in order of energy; only 16 bands round the valence top were kept for each spin, and any others lie in the grey areas. Rings mark the band edges.

F3-2, an ordering of polymorph F3, has 42 atoms in the cell that was calculated.
Relaxed:
P1; a 7.705, b 10.618, c 13.725, α 101.1, β 98.0, γ 90.2
Li 0.178 0.185 0.702
Li 0.041 0.040 0.158
Li 0.462 0.462 0.846
Li 0.325 0.324 0.296
Li 0.674 0.665 0.701
Li 0.537 0.539 0.155
Li 0.891 0.890 0.562
Li 0.824 0.825 0.298
Fe 0.098 0.099 0.424
Fe 0.394 0.394 0.576
Fe 0.614 0.613 0.423
Fe 0.959 0.959 0.838
Sn 0.256 0.253 0.004
Sn 0.746 0.749 0.004
Br 0.542 0.793 0.140
Br 0.448 0.211 0.859
Br 0.482 0.718 0.860
Br 0.388 0.150 0.565
Br 0.396 0.633 0.565
Br 0.308 0.074 0.295
Br 0.836 0.081 0.294
Br 0.232 0.001 0.994
Br 0.765 0.996 0.994
Br 0.166 0.922 0.722
Br 0.695 0.938 0.722
Br 0.597 0.368 0.437
Br 0.603 0.847 0.430
Br 0.529 0.276 0.139
Br 0.045 0.288 0.138
Br 0.963 0.722 0.860
Br 0.967 0.208 0.860
Br 0.870 0.642 0.563
Br 0.913 0.139 0.564
Br 0.810 0.567 0.293
Br 0.341 0.573 0.295
Br 0.747 0.504 0.998
Br 0.253 0.495 0.998
Br 0.661 0.418 0.706
Br 0.193 0.435 0.706
Br 0.111 0.868 0.429
Br 0.122 0.351 0.437
Br 0.024 0.783 0.139
Li has 6 Br at 2.55–2.87 Å; Fe has 6 Br at 2.39–2.76 Å; Sn has 6 Br at 2.58–2.73 Å.
By those neighbours, the Li polyhedra share edges with one another and form sheets; the Fe polyhedra share edges with one another and form isolated groups; no two Sn share an anion. All the bonds between cations and anions together form sheets.
Volume 25.97 Å³/atom. Energy +12.9 meV/atom above DFT's lowest, where the learned potential had +13.8 above its own lowest of these.
On the final k-mesh, 3×3×2, the largest force is 0.029 eV/Å.
The gap is 0.76 eV, and the smallest direct one 0.92 eV.
The valence top lies at k = (0.000, 0.000, 0.000) in the calculated cell's axes in the up spin, and is, by the weights at the k-mesh's own edge, 79% Br p and 21% Fe d. Its inverse masses along x, y and z are 0.55, 0.04 and 0.09 per electron mass.
The conduction bottom lies at k = (-0.333, 0.333, 0.000) in the calculated cell's axes in the down spin, and is, by the weights at the k-mesh's own edge, 85% Fe d and 13% Br p. Its inverse masses along x, y and z are 0.06, 0.04 and 0.01 per electron mass.
The net moment's size is 20.00 μB for the 42 atoms, with Fe 3.86 to 3.90 and Br 0.01 to 0.20 in the atoms' spheres.
The relaxation and the bands in r²SCAN+rVV10 took 146.57 CPU core-hours.

S1, one ordering of polymorph F1, has 21 atoms in the cell that was calculated.
Its relaxation, from the learned potential's structure, with the volume in Å³/atom, the pressure in GPa, the largest force in eV/Å and the energy in meV/atom above the last step's:
25.223 +0.92 0.267 +1.77
25.730 +0.36 0.239 +0.93
25.766 +0.04 0.071 +0.17
25.677 +0.01 0.095 +0.27
25.727 +0.01 0.017 0.00
Relaxed:
P-1; a 6.525, b 7.298, c 11.808, α 91.4, β 106.0, γ 90.0
Li 2i 0.643 0.788 0.786
Li 2i 0.075 0.647 0.647
Fe 2i 0.791 0.082 0.081
Sn 1h 0.500 0.500 0.500
Br 2i 0.425 0.230 0.998
Br 2i 0.029 0.622 0.864
Br 2i 0.860 0.101 0.869
Br 2i 0.444 0.468 0.711
Br 2i 0.265 0.969 0.725
Br 2i 0.860 0.325 0.570
Br 2i 0.699 0.813 0.569
Li has 6 Br at 2.67–2.74 Å; Fe has 6 Br at 2.45–2.69 Å; Sn has 6 Br at 2.61–2.63 Å.
By those neighbours, the Li polyhedra share edges with one another and form chains; the Fe polyhedra share edges with one another and form chains; no two Sn share an anion. All the bonds between cations and anions together form sheets.

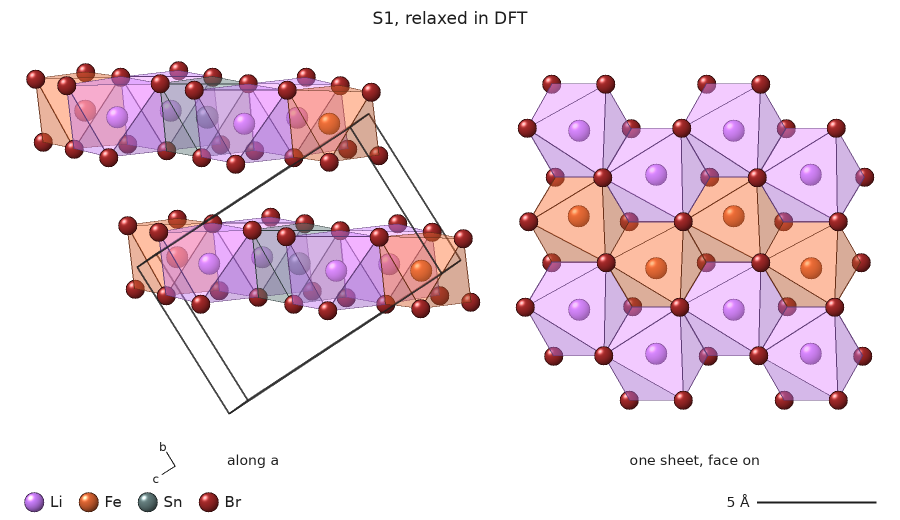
S1, relaxed in DFT, seen along a (left) and as one sheet, face on (right), with its conventional cell outlined. Polyhedra are drawn round Li, Fe and Sn.

Volume 25.73 Å³/atom. Energy 0.0 meV/atom above DFT's lowest, where the learned potential had 0.0 above its own lowest of these.
On the final k-mesh, 4×3×2, the largest force is 0.024 eV/Å.
The gap is 1.24 eV, and the smallest direct one 1.40 eV.
The valence top lies at U_2 in the up spin, and is, by the weights at the k-mesh's own edge, 80% Br p and 19% Fe d. Its inverse masses along x, y and z are 0.33, 0.09 and 0.86 per electron mass.
The conduction bottom lies at Γ in the down spin, and is, by the weights at the k-mesh's own edge, 93% Fe d and 6% Br p. Its inverse masses along x, y and z are 0.47, 0.14 and 0.09 per electron mass.
The net moment's size is 10.00 μB for the 21 atoms, with Fe 3.89 and Br 0.01 to 0.19 in the atoms' spheres.
The relaxation and the bands in r²SCAN+rVV10 took 26.6 CPU core-hours.
The bands nearest the valence top, in eV from it, for the up spin:
Γ: -0.30 -0.15 -0.13 -0.06 2.33 5.58 5.79 5.96
X: -0.42 -0.30 -0.12 -0.10 2.41 5.76 6.06 6.11
Y: -0.28 -0.28 -0.10 -0.08 2.31 5.72 5.91 6.03
Z: -0.33 -0.18 -0.09 -0.05 2.39 5.79 5.93 5.95
R_2: -0.27 -0.26 -0.10 -0.09 2.37 5.87 6.08 6.12
T_2: -0.28 -0.21 -0.09 -0.08 2.30 5.78 5.95 6.04
U_2: -0.37 -0.24 -0.11 0.01 2.41 5.70 5.93 6.21
V_2: -0.30 -0.30 -0.13 -0.09 2.36 5.79 5.94 6.20
0.5 of the way from Γ to X: -0.34 -0.24 -0.11 -0.07 2.38 5.75 5.87 6.03
0.5 of the way from Y to Γ: -0.30 -0.24 -0.10 -0.05 2.34 5.78 5.87 6.02
0.5 of the way from Γ to Z: -0.34 -0.18 -0.10 -0.05 2.36 5.67 5.84 6.00
0.5 of the way from R_2 to Γ: -0.31 -0.25 -0.14 -0.02 2.36 5.87 6.04 6.05
0.5 of the way from Γ to T_2: -0.30 -0.24 -0.09 -0.01 2.33 5.82 5.85 6.06
0.5 of the way from U_2 to Γ: -0.33 -0.28 -0.11 -0.03 2.40 5.79 5.87 6.07
0.5 of the way from Γ to V_2: -0.31 -0.27 -0.15 -0.04 2.37 5.82 5.96 6.09
The bands nearest the valence top, in eV from it, for the down spin:
Γ: -0.38 -0.28 -0.27 -0.14 1.25 1.33 1.35 1.44
X: -0.54 -0.38 -0.35 -0.35 1.28 1.29 1.34 1.42
Y: -0.39 -0.36 -0.33 -0.32 1.27 1.32 1.39 1.41
Z: -0.43 -0.33 -0.27 -0.18 1.26 1.32 1.34 1.44
R_2: -0.47 -0.43 -0.39 -0.36 1.28 1.31 1.41 1.43
T_2: -0.44 -0.39 -0.34 -0.28 1.27 1.31 1.39 1.41
U_2: -0.46 -0.36 -0.32 -0.24 1.27 1.31 1.34 1.42
V_2: -0.48 -0.42 -0.38 -0.36 1.28 1.31 1.41 1.42
0.5 of the way from Γ to X: -0.51 -0.36 -0.28 -0.26 1.27 1.32 1.33 1.43
0.5 of the way from Y to Γ: -0.44 -0.41 -0.23 -0.19 1.30 1.32 1.36 1.41
0.5 of the way from Γ to Z: -0.43 -0.33 -0.26 -0.17 1.26 1.32 1.35 1.44
0.5 of the way from R_2 to Γ: -0.55 -0.44 -0.34 -0.21 1.29 1.34 1.37 1.38
0.5 of the way from Γ to T_2: -0.42 -0.39 -0.22 -0.20 1.30 1.32 1.35 1.40
0.5 of the way from U_2 to Γ: -0.51 -0.34 -0.31 -0.23 1.27 1.32 1.33 1.43
0.5 of the way from Γ to V_2: -0.50 -0.42 -0.33 -0.27 1.28 1.34 1.39 1.41
The density of states per eV and atom, smeared by 0.1 eV, against the energy in eV from the valence top. An orbital's share counts only what lies in the atoms' spheres. Energies with no states are left out. Columns: total, Fe d, Br p, Sn s, Sn p, up, down.
-6.8: 0.20 0.00 0.04 0.06 0.00 0.10 0.10
-6.6: 0.26 0.00 0.05 0.07 0.00 0.13 0.13
-6.4: 0.01 0.00 0.00 0.00 0.00 0.00 0.00
-5.2: 0.06 0.04 0.01 0.00 0.00 0.06 0.00
-5.0: 0.75 0.53 0.08 0.00 0.00 0.75 0.00
-4.8: 1.02 0.77 0.08 0.00 0.00 1.02 0.00
-4.6: 0.54 0.44 0.03 0.00 0.00 0.54 0.00
-4.4: 0.04 0.02 0.01 0.00 0.00 0.04 0.00
-4.2: 0.20 0.03 0.07 0.00 0.00 0.14 0.06
-4.0: 0.31 0.02 0.12 0.00 0.00 0.14 0.17
-3.8: 0.46 0.02 0.18 0.00 0.01 0.22 0.24
-3.6: 0.79 0.01 0.34 0.00 0.07 0.37 0.43
-3.4: 0.63 0.01 0.27 0.00 0.06 0.33 0.30
-3.2: 0.52 0.01 0.24 0.00 0.01 0.26 0.26
-3.0: 0.76 0.03 0.35 0.00 0.01 0.28 0.48
-2.8: 0.86 0.04 0.40 0.00 0.00 0.32 0.54
-2.6: 0.94 0.06 0.43 0.00 0.00 0.48 0.46
-2.4: 0.78 0.07 0.36 0.00 0.00 0.29 0.49
-2.2: 0.90 0.07 0.43 0.00 0.00 0.43 0.47
-2.0: 0.90 0.05 0.45 0.00 0.00 0.45 0.44
-1.8: 0.92 0.04 0.49 0.00 0.00 0.48 0.44
-1.6: 1.17 0.04 0.64 0.00 0.00 0.55 0.62
-1.4: 1.33 0.03 0.75 0.00 0.00 0.64 0.69
-1.2: 1.26 0.03 0.74 0.00 0.00 0.59 0.67
-1.0: 1.38 0.03 0.83 0.00 0.00 0.70 0.68
-0.8: 1.43 0.02 0.88 0.00 0.00 0.77 0.66
-0.6: 1.52 0.02 0.97 0.00 0.00 0.80 0.72
-0.4: 1.37 0.04 0.89 0.00 0.00 0.72 0.65
-0.2: 0.80 0.07 0.50 0.00 0.00 0.52 0.29
0.0: 0.28 0.04 0.17 0.00 0.00 0.27 0.02
0.2: 0.01 0.00 0.01 0.00 0.00 0.01 0.00
1.0: 0.01 0.00 0.00 0.00 0.00 0.00 0.01
1.2: 0.31 0.24 0.02 0.00 0.00 0.00 0.31
1.4: 0.90 0.70 0.07 0.00 0.00 0.00 0.90
1.6: 0.21 0.16 0.02 0.00 0.00 0.00 0.21
1.8: 0.07 0.04 0.01 0.00 0.00 0.00 0.07
2.0: 0.36 0.23 0.08 0.00 0.00 0.00 0.36
2.2: 0.52 0.26 0.14 0.02 0.00 0.05 0.47
2.4: 0.45 0.07 0.18 0.07 0.00 0.17 0.28
2.6: 0.04 0.00 0.02 0.01 0.00 0.01 0.02
5.6: 0.04 0.00 0.01 0.00 0.00 0.04 0.00
5.8: 0.28 0.00 0.04 0.00 0.03 0.24 0.04
6.0: 0.50 0.00 0.07 0.00 0.10 0.30 0.21

S100, an ordered state, has 42 atoms in the cell that was calculated.
Relaxed:
P1; a 6.539, b 13.701, c 13.781, α 65.2, β 76.4, γ 85.6
Li 0.258 0.259 0.748
Li 0.747 0.756 0.248
Li 0.671 0.093 0.957
Li 0.314 0.754 0.105
Li 0.603 0.755 0.538
Li 0.397 0.256 0.455
Li 0.036 0.754 0.677
Li 0.964 0.257 0.314
Fe 0.894 0.753 0.969
Fe 0.118 0.262 0.018
Fe 0.526 0.258 0.183
Fe 0.472 0.752 0.809
Sn 0.176 0.755 0.392
Sn 0.824 0.259 0.599
Br 0.936 0.128 0.784
Br 0.089 0.876 0.200
Br 0.780 0.136 0.097
Br 0.225 0.870 0.906
Br 0.676 0.877 0.045
Br 0.299 0.126 0.951
Br 0.498 0.134 0.653
Br 0.049 0.136 0.510
Br 0.951 0.877 0.480
Br 0.967 0.635 0.147
Br 0.037 0.377 0.846
Br 0.791 0.869 0.778
Br 0.211 0.141 0.216
Br 0.506 0.877 0.340
Br 0.263 0.632 0.583
Br 0.739 0.380 0.407
Br 0.131 0.638 0.877
Br 0.871 0.372 0.116
Br 0.323 0.381 0.254
Br 0.677 0.631 0.739
Br 0.844 0.634 0.443
Br 0.402 0.634 0.302
Br 0.605 0.374 0.692
Br 0.615 0.137 0.359
Br 0.383 0.875 0.636
Br 0.441 0.366 0.990
Br 0.566 0.641 0.004
Br 0.161 0.376 0.550
Li has 4 or 6 Br at 2.46–2.77 Å; Fe has 6 Br at 2.39–2.72 Å; Sn has 6 Br at 2.58–2.66 Å.
By those neighbours, the Li polyhedra share corners and edges with one another and form chains; the Fe polyhedra share edges with one another and form chains; no two Sn share an anion. All the bonds between cations and anions together form sheets.
Volume 25.92 Å³/atom. Energy +8.1 meV/atom above DFT's lowest, where the learned potential had +7.9 above its own lowest of these.
On the final k-mesh, 4×2×2, the largest force is 0.044 eV/Å.
The gap is 0.91 eV, and the smallest direct one 1.18 eV.
The valence top lies at k = (0.000, 0.500, 0.000) in the calculated cell's axes in the up spin, and is, by the weights at the k-mesh's own edge, 80% Br p and 19% Fe d. Its inverse masses along x, y and z are 0.38, 0.55 and 0.45 per electron mass.
The conduction bottom lies at k = (0.000, 0.000, 0.000) in the calculated cell's axes in the down spin, and is, by the weights at the k-mesh's own edge, 94% Fe d and 5% Br p. Its inverse masses along x, y and z are 0.42, 0.03 and 0.02 per electron mass.
The net moment's size is 20.00 μB for the 42 atoms, with Fe 3.88 to 3.90 and Br 0.00 to 0.24 in the atoms' spheres.
The relaxation and the bands in r²SCAN+rVV10 took 115.87 CPU core-hours.

S111, an ordered state, has 63 atoms in the cell that was calculated.
Relaxed:
P1; a 9.793, b 13.723, c 14.060, α 109.6, β 104.5, γ 102.9
Li 0.538 0.375 0.034
Li 0.118 0.955 0.307
Li 0.665 0.334 0.834
Li 0.402 0.237 0.449
Li 0.219 0.711 0.360
Li 0.794 0.288 0.633
Li 0.933 0.427 0.216
Li 0.073 0.577 0.787
Li 0.895 0.044 0.696
Li 0.445 0.625 0.976
Li 0.600 0.762 0.552
Li 0.737 0.905 0.116
Fe 0.025 0.180 0.261
Fe 0.627 0.147 0.069
Fe 0.702 0.522 0.599
Fe 0.308 0.484 0.404
Fe 0.359 0.852 0.929
Fe 0.984 0.826 0.740
Sn 0.500 0.999 0.498
Sn 0.170 0.329 0.835
Sn 0.836 0.667 0.170
Br 0.386 0.246 0.823
Br 0.289 0.084 0.515
Br 0.486 0.008 0.879
Br 0.183 0.325 0.456
Br 0.577 0.380 0.658
Br 0.092 0.947 0.669
Br 0.013 0.201 0.632
Br 0.283 0.479 0.773
Br 0.386 0.854 0.565
Br 0.228 0.106 0.242
Br 0.441 0.227 0.099
Br 0.809 0.266 0.268
Br 0.862 0.068 0.064
Br 0.665 0.133 0.703
Br 0.047 0.582 0.152
Br 0.952 0.420 0.846
Br 0.154 0.341 0.211
Br 0.849 0.658 0.791
Br 0.242 0.718 0.992
Br 0.756 0.286 0.009
Br 0.670 0.535 0.964
Br 0.951 0.812 0.103
Br 0.049 0.187 0.896
Br 0.898 0.442 0.576
Br 0.108 0.560 0.425
Br 0.474 0.598 0.604
Br 0.530 0.400 0.401
Br 0.323 0.466 0.037
Br 0.716 0.918 0.487
Br 0.621 0.750 0.182
Br 0.818 0.674 0.544
Br 0.517 0.993 0.126
Br 0.909 0.049 0.325
Br 0.427 0.617 0.344
Br 0.341 0.867 0.297
Br 0.619 0.147 0.436
Br 0.717 0.519 0.231
Br 0.560 0.773 0.910
Br 0.776 0.894 0.759
Br 0.142 0.933 0.935
Br 0.195 0.733 0.730
Br 0.995 0.799 0.371
Li has 6 Br at 2.57–2.88 Å; Fe has 6 Br at 2.38–2.79 Å; Sn has 6 Br at 2.56–2.71 Å.
By those neighbours, the Li polyhedra share corners, edges and faces with one another and form sheets; the Fe polyhedra share edges with one another and form chains; no two Sn share an anion. All the bonds between cations and anions together form a three-dimensional network.
Volume 25.76 Å³/atom. Energy +7.6 meV/atom above DFT's lowest, where the learned potential had +8.3 above its own lowest of these.
On the final k-mesh, 3×2×2, the largest force is 0.016 eV/Å.
The gap is 1.19 eV, and the smallest direct one 1.36 eV.
The valence top lies at k = (0.000, 0.000, 0.500) in the calculated cell's axes in the up spin, and is, by the weights at the k-mesh's own edge, 78% Br p and 21% Fe d. Its inverse masses along x, y and z are 0.12, 0.12 and 0.05 per electron mass.
The conduction bottom lies at k = (0.000, 0.000, 0.000) in the calculated cell's axes in the down spin, and is, by the weights at the k-mesh's own edge, 94% Fe d and 5% Br p. Its inverse masses along x, y and z are 0.09, 0.04 and 0.14 per electron mass.
The net moment's size is 30.00 μB for the 63 atoms, with Fe 3.87 to 3.90 and Br 0.01 to 0.23 in the atoms' spheres.
The relaxation and the bands in r²SCAN+rVV10 took 173.7 CPU core-hours.

S1226, an ordered state, has 42 atoms in the cell that was calculated.
Relaxed:
P1; a 7.438, b 12.870, c 13.776, α 90.2, β 103.3, γ 91.2
Li 0.950 0.061 0.120
Li 0.533 0.208 0.980
Li 0.055 0.357 0.979
Li 0.889 0.009 0.879
Li 0.451 0.562 0.122
Li 0.037 0.706 0.981
Li 0.556 0.858 0.982
Li 0.389 0.509 0.878
Fe 0.308 0.036 0.721
Fe 0.476 0.021 0.185
Fe 0.808 0.537 0.720
Fe 0.977 0.520 0.186
Sn 0.774 0.206 0.512
Sn 0.272 0.707 0.511
Br 0.239 0.058 0.265
Br 0.095 0.356 0.216
Br 0.707 0.153 0.203
Br 0.535 0.452 0.739
Br 0.331 0.202 0.796
Br 0.061 0.433 0.800
Br 0.873 0.183 0.966
Br 0.407 0.383 0.029
Br 0.354 0.025 0.008
Br 0.755 0.204 0.688
Br 0.065 0.292 0.500
Br 0.512 0.298 0.409
Br 0.769 0.026 0.453
Br 0.309 0.039 0.555
Br 0.740 0.557 0.265
Br 0.593 0.856 0.215
Br 0.206 0.653 0.202
Br 0.036 0.951 0.740
Br 0.832 0.701 0.797
Br 0.561 0.933 0.802
Br 0.376 0.683 0.967
Br 0.909 0.883 0.030
Br 0.855 0.523 0.009
Br 0.256 0.706 0.687
Br 0.563 0.792 0.497
Br 0.011 0.798 0.407
Br 0.268 0.526 0.452
Br 0.809 0.541 0.555
Li has 4 or 5 Br at 2.52–3.10 Å (uncounted ones from 3.14); Fe has 4 Br at 2.29–2.40 Å; Sn has 4 Br at 2.45–2.46 Å.
By those neighbours, the Li polyhedra share corners and edges with one another and form sheets; no two Fe share an anion; no two Sn share an anion. All the bonds between cations and anions together form isolated groups and sheets.
Volume 30.54 Å³/atom. Energy +44.7 meV/atom above DFT's lowest, where the learned potential had +37.1 above its own lowest of these.
On the final k-mesh, 3×2×2, the largest force is 0.022 eV/Å.
The gap is 1.26 eV, and the smallest direct one 1.45 eV.
The valence top lies at k = (0.000, 0.000, 0.000) in the calculated cell's axes in the up spin, and is, by the weights at the k-mesh's own edge, 84% Br p and 14% Fe d. Its inverse masses along x, y and z are 0.41, 1.77 and 0.03 per electron mass.
The conduction bottom lies at k = (0.000, 0.000, 0.500) in the calculated cell's axes in the down spin, and is, by the weights at the k-mesh's own edge, 89% Fe d and 10% Br p. Its inverse masses along x, y and z are 0.12, 0.05 and 0.00 per electron mass.
The net moment's size is 20.00 μB for the 42 atoms, with Fe 3.81 to 3.82 and Br 0.00 to 0.24 in the atoms' spheres.
The relaxation and the bands in r²SCAN+rVV10 took 99.4 CPU core-hours.

S1407, an ordered state, has 42 atoms in the cell that was calculated.
Relaxed:
P1; a 7.731, b 12.967, c 13.103, α 90.9, β 90.7, γ 93.1
Li 0.807 0.692 0.476
Li 0.613 0.443 0.458
Li 0.207 0.589 0.966
Li 0.220 0.328 0.977
Li 0.573 0.530 0.201
Li 0.072 0.468 0.259
Li 0.434 0.527 0.720
Li 0.907 0.511 0.756
Fe 0.292 0.712 0.469
Fe 0.311 0.247 0.414
Fe 0.701 0.750 0.963
Fe 0.721 0.304 0.968
Sn 0.222 0.925 0.114
Sn 0.818 0.047 0.636
Br 0.067 0.807 0.406
Br 0.050 0.290 0.334
Br 0.672 0.716 0.136
Br 0.793 0.447 0.075
Br 0.939 0.672 0.882
Br 0.955 0.199 0.979
Br 0.207 0.650 0.629
Br 0.373 0.346 0.566
Br 0.731 0.925 0.946
Br 0.290 0.076 0.453
Br 0.817 0.549 0.340
Br 0.282 0.471 0.108
Br 0.185 0.440 0.823
Br 0.707 0.568 0.615
Br 0.229 0.955 0.930
Br 0.540 0.070 0.718
Br 0.785 0.070 0.451
Br 0.492 0.981 0.203
Br 0.986 0.011 0.197
Br 0.179 0.735 0.135
Br 0.468 0.210 0.013
Br 0.454 0.684 0.868
Br 0.036 0.178 0.697
Br 0.923 0.876 0.675
Br 0.547 0.297 0.309
Br 0.549 0.813 0.467
Br 0.337 0.562 0.368
Br 0.676 0.367 0.803
Li has 4 to 6 Br at 2.51–3.08 Å; Fe has 4 Br at 2.28–2.40 Å; Sn has 4 Br at 2.45–2.48 Å.
By those neighbours, the Li polyhedra share corners and edges with one another and form sheets; no two Fe share an anion; no two Sn share an anion. All the bonds between cations and anions together form isolated groups and sheets.
Volume 31.22 Å³/atom. Energy +48.3 meV/atom above DFT's lowest, where the learned potential had +41.2 above its own lowest of these.
On the final k-mesh, 3×2×2, the largest force is 0.029 eV/Å.
The gap is 1.35 eV, and the smallest direct one 1.62 eV.
The valence top lies at k = (0.000, 0.000, 0.000) in the calculated cell's axes in the up spin, and is, by the weights at the k-mesh's own edge, 85% Br p and 14% Fe d. Its inverse masses along x, y and z are 1.52, 0.04 and 0.01 per electron mass.
The conduction bottom lies at k = (0.000, 0.000, 0.500) in the calculated cell's axes in the down spin, and is, by the weights at the k-mesh's own edge, 88% Fe d and 11% Br p. Its inverse masses along x, y and z are 0.08, 0.04 and 0.08 per electron mass.
The net moment's size is 20.00 μB for the 42 atoms, with Fe 3.80 to 3.82 and Br 0.00 to 0.26 in the atoms' spheres.
The relaxation and the bands in r²SCAN+rVV10 took 310.5 CPU core-hours.

S1497, an ordered state, has 21 atoms in the cell that was calculated.
Relaxed:
P1; a 7.241, b 7.384, c 12.977, α 104.7, β 104.2, γ 91.7
Li 0.390 0.310 0.484
Li 0.003 0.921 0.215
Li 0.186 0.344 0.138
Li 0.324 0.681 0.979
Fe 0.617 0.106 0.048
Fe 0.342 0.431 0.734
Sn 0.777 0.935 0.492
Br 0.065 0.472 0.796
Br 0.347 0.986 0.900
Br 0.632 0.897 0.161
Br 0.161 0.243 0.304
Br 0.988 0.761 0.388
Br 0.765 0.265 0.479
Br 0.868 0.920 0.683
Br 0.599 0.509 0.892
Br 0.116 0.652 0.104
Br 0.340 0.125 0.620
Br 0.465 0.767 0.386
Br 0.900 0.103 0.990
Br 0.368 0.622 0.618
Br 0.565 0.392 0.157
Li has 4 or 5 Br at 2.43–2.90 Å; Fe has 4 Br at 2.33–2.37 Å; Sn has 4 Br at 2.43–2.49 Å.
By those neighbours, the Li polyhedra share corners with one another and form sheets; no two Fe share an anion; no two Sn share an anion. All the bonds between cations and anions together form a three-dimensional network.
Volume 30.83 Å³/atom. Energy +49.5 meV/atom above DFT's lowest, where the learned potential had +44.3 above its own lowest of these.
On the final k-mesh, 4×3×2, the largest force is 0.063 eV/Å.
The gap is 1.64 eV, and the smallest direct one 1.87 eV.
The valence top lies at Γ in the up spin, and is, by the weights at the k-mesh's own edge, 86% Br p and 12% Fe d. Its inverse masses along x, y and z are 0.39, 0.74 and 0.67 per electron mass.
The conduction bottom lies at Y in the down spin, and is, by the weights at the k-mesh's own edge, 89% Fe d and 10% Br p. Its inverse masses along x, y and z are 0.03, 0.16 and 0.00 per electron mass.
The net moment's size is 10.00 μB for the 21 atoms, with Fe 3.81 and Br 0.00 to 0.19 in the atoms' spheres.
The relaxation and the bands in r²SCAN+rVV10 took 21.08 CPU core-hours.

S178, an ordered state, assigned to no polymorph, has 42 atoms in the cell that was calculated.
Relaxed:
P1; a 9.126, b 9.843, c 12.820, α 87.3, β 70.6, γ 87.3
Li 0.030 0.713 0.678
Li 0.787 0.475 0.255
Li 0.610 0.145 0.531
Li 0.384 0.851 0.462
Li 0.522 0.718 0.176
Li 0.464 0.286 0.816
Li 0.111 0.148 0.034
Li 0.891 0.851 0.963
Fe 0.182 0.577 0.397
Fe 0.817 0.418 0.599
Fe 0.680 0.576 0.892
Fe 0.308 0.411 0.101
Sn 0.751 0.001 0.249
Sn 0.248 0.998 0.747
Br 0.682 0.402 0.461
Br 0.080 0.339 0.476
Br 0.984 0.101 0.874
Br 0.744 0.192 0.681
Br 0.331 0.243 0.664
Br 0.871 0.034 0.401
Br 0.251 0.806 0.314
Br 0.662 0.750 0.330
Br 0.121 0.963 0.594
Br 0.014 0.897 0.121
Br 0.910 0.663 0.517
Br 0.929 0.464 0.762
Br 0.071 0.539 0.230
Br 0.297 0.599 0.542
Br 0.196 0.398 0.954
Br 0.584 0.336 0.977
Br 0.483 0.100 0.373
Br 0.246 0.191 0.182
Br 0.831 0.244 0.156
Br 0.375 0.035 0.900
Br 0.754 0.805 0.814
Br 0.165 0.753 0.830
Br 0.624 0.962 0.095
Br 0.512 0.895 0.620
Br 0.413 0.661 0.016
Br 0.431 0.464 0.263
Br 0.566 0.535 0.733
Br 0.800 0.598 0.042
Li has 5 or 6 Br at 2.58–2.96 Å; Fe has 6 Br at 2.37–2.75 Å; Sn has 6 Br at 2.57–2.69 Å.
By those neighbours, the Li polyhedra share corners and edges with one another and form sheets; the Fe polyhedra share edges with one another and form chains; no two Sn share an anion. All the bonds between cations and anions together form a three-dimensional network.
Volume 25.82 Å³/atom. Energy +10.8 meV/atom above DFT's lowest, where the learned potential had +11.4 above its own lowest of these.
On the final k-mesh, 3×3×2, the largest force is 0.036 eV/Å.
The gap is 1.18 eV, and the smallest direct one 1.37 eV.
The valence top lies at k = (-0.333, 0.333, 0.500) in the calculated cell's axes in the up spin, and is, by the weights at the k-mesh's own edge, 78% Br p and 21% Fe d. Its inverse masses along x, y and z are 0.35, 0.67 and 0.19 per electron mass.
The conduction bottom lies at k = (0.000, 0.000, 0.000) in the calculated cell's axes in the down spin, and is, by the weights at the k-mesh's own edge, 93% Fe d and 6% Br p. Its inverse masses along x, y and z are 0.17, 0.03 and 0.29 per electron mass.
The net moment's size is 20.00 μB for the 42 atoms, with Fe 3.87 to 3.90 and Br 0.01 to 0.24 in the atoms' spheres.
The relaxation and the bands in r²SCAN+rVV10 took 188.23 CPU core-hours.

S18, one ordering of polymorph F3, has 21 atoms in the cell that was calculated.
Its relaxation, from the learned potential's structure, with the volume in Å³/atom, the pressure in GPa, the largest force in eV/Å and the energy in meV/atom above the last step's:
25.303 +0.97 0.261 +2.05
25.812 +0.52 0.238 +1.09
25.881 -0.06 0.063 +0.13
25.952 +0.02 0.025 0.00
Relaxed:
C2/m; a 6.520, b 26.712, c 6.591, α 90.0, β 108.3, γ 90.0
Li 4h 0.000 0.357 0.500
Li 4h 0.000 0.074 0.500
Fe 4h 0.000 0.209 0.500
Sn 2d 0.500 0.000 0.500
Br 8j 0.261 0.070 0.257
Br 8j 0.249 0.282 0.729
Br 8j 0.229 0.148 0.743
Br 4i 0.250 0.000 0.740
Li has 6 Br at 2.68–2.73 Å; Fe has 6 Br at 2.44–2.68 Å; Sn has 6 Br at 2.60–2.64 Å.
By those neighbours, the Li polyhedra share edges with one another and form chains; the Fe polyhedra share edges with one another and form chains; no two Sn share an anion. All the bonds between cations and anions together form sheets.

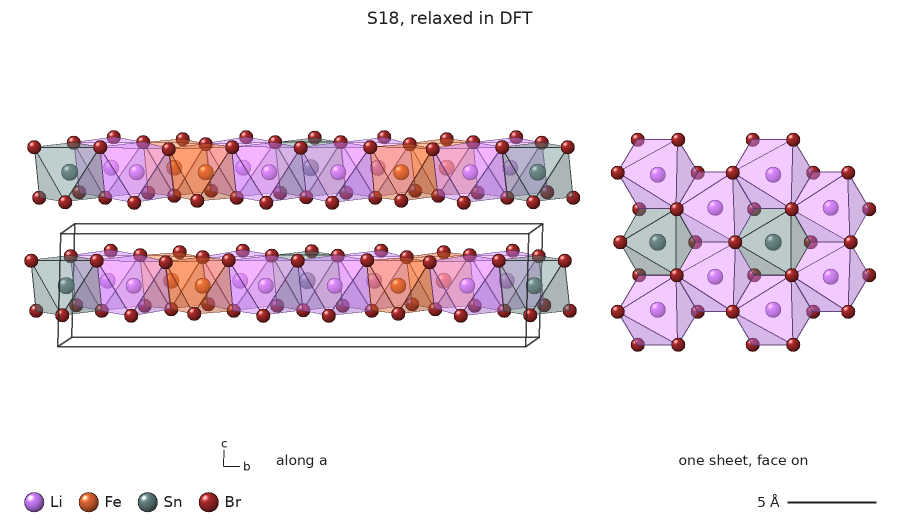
S18, relaxed in DFT, seen along a (left) and as one sheet, face on (right), with its conventional cell outlined. Polyhedra are drawn round Li, Fe and Sn.

Volume 25.95 Å³/atom. Energy +0.8 meV/atom above DFT's lowest, where the learned potential had +0.7 above its own lowest of these.
On the final k-mesh, 4×4×2, the largest force is 0.041 eV/Å.
The gap is 1.16 eV, and the smallest direct one 1.39 eV.
The valence top lies at Γ in the up spin, and is, by the weights at the k-mesh's own edge, 80% Br p and 19% Fe d. Its inverse masses along x, y and z are 0.49, 0.38 and 0.95 per electron mass.
The conduction bottom lies at Γ in the down spin, and is, by the weights at the k-mesh's own edge, 93% Fe d and 5% Br p. Its inverse masses along x, y and z are 0.48, 0.13 and 0.10 per electron mass.
The net moment's size is 10.00 μB for the 21 atoms, with Fe 3.89 and Br 0.00 to 0.20 in the atoms' spheres.
The relaxation and the bands in r²SCAN+rVV10 took 34.77 CPU core-hours.
The bands nearest the valence top, in eV from it, for the up spin:
Γ: -0.31 -0.30 -0.25 0.00 2.17 5.48 5.61 5.80
Y: -0.30 -0.30 -0.26 -0.03 2.21 5.52 5.56 5.87
M: -0.51 -0.41 -0.27 -0.12 2.38 5.85 5.98 6.14
A: -0.49 -0.43 -0.23 -0.14 2.39 5.72 5.94 6.13
L_2: -0.32 -0.30 -0.17 -0.17 2.07 5.43 5.65 5.78
V_2: -0.34 -0.31 -0.24 -0.21 2.35 5.80 6.02 6.10
0.5 of the way from Γ to Y: -0.31 -0.30 -0.25 -0.02 2.19 5.47 5.63 5.85
0.5 of the way from Y to M: -0.45 -0.36 -0.20 -0.18 2.32 5.76 5.90 5.95
0.5 of the way from M to A: -0.52 -0.42 -0.25 -0.13 2.39 5.78 5.96 6.13
0.5 of the way from A to Γ: -0.41 -0.38 -0.19 -0.16 2.31 5.71 5.80 5.97
0.5 of the way from L_2 to Γ: -0.38 -0.34 -0.22 -0.06 2.16 5.57 5.79 5.87
0.5 of the way from Γ to V_2: -0.40 -0.29 -0.25 -0.15 2.29 5.78 5.81 5.95
The bands nearest the valence top, in eV from it, for the down spin:
Γ: -0.40 -0.36 -0.33 -0.23 1.16 1.22 1.25 1.32
Y: -0.43 -0.34 -0.34 -0.23 1.17 1.20 1.25 1.31
M: -0.66 -0.56 -0.45 -0.43 1.19 1.23 1.24 1.33
A: -0.60 -0.54 -0.46 -0.46 1.19 1.22 1.25 1.33
L_2: -0.60 -0.49 -0.45 -0.44 1.17 1.17 1.28 1.29
V_2: -0.56 -0.55 -0.48 -0.39 1.25 1.25 1.30 1.30
0.5 of the way from Γ to Y: -0.46 -0.35 -0.33 -0.23 1.16 1.21 1.25 1.32
0.5 of the way from Y to M: -0.56 -0.54 -0.41 -0.40 1.18 1.22 1.24 1.33
0.5 of the way from M to A: -0.66 -0.60 -0.44 -0.44 1.19 1.22 1.24 1.33
0.5 of the way from A to Γ: -0.59 -0.51 -0.41 -0.36 1.17 1.23 1.23 1.34
0.5 of the way from L_2 to Γ: -0.46 -0.44 -0.41 -0.35 1.19 1.26 1.28 1.29
0.5 of the way from Γ to V_2: -0.53 -0.50 -0.36 -0.31 1.20 1.26 1.28 1.30
The density of states per eV and atom, smeared by 0.1 eV, against the energy in eV from the valence top. An orbital's share counts only what lies in the atoms' spheres. Energies with no states are left out. Columns: total, Fe d, Br p, Sn s, Sn p, up, down.
-7.0: 0.04 0.00 0.01 0.01 0.00 0.02 0.02
-6.8: 0.36 0.00 0.07 0.10 0.00 0.18 0.18
-6.6: 0.08 0.00 0.02 0.02 0.00 0.04 0.04
-5.4: 0.01 0.00 0.00 0.00 0.00 0.01 0.00
-5.2: 0.32 0.23 0.03 0.00 0.00 0.32 0.00
-5.0: 0.95 0.69 0.09 0.00 0.00 0.95 0.00
-4.8: 0.93 0.73 0.06 0.00 0.00 0.93 0.00
-4.6: 0.17 0.14 0.01 0.00 0.00 0.17 0.00
-4.4: 0.10 0.02 0.03 0.00 0.00 0.08 0.02
-4.2: 0.26 0.03 0.09 0.00 0.00 0.14 0.12
-4.0: 0.36 0.02 0.14 0.00 0.00 0.17 0.19
-3.8: 0.57 0.01 0.24 0.00 0.04 0.27 0.30
-3.6: 0.77 0.01 0.33 0.00 0.07 0.38 0.39
-3.4: 0.57 0.01 0.25 0.00 0.04 0.29 0.27
-3.2: 0.63 0.02 0.29 0.00 0.01 0.27 0.37
-3.0: 0.85 0.04 0.39 0.00 0.00 0.29 0.56
-2.8: 0.86 0.05 0.39 0.00 0.00 0.41 0.45
-2.6: 0.84 0.06 0.39 0.00 0.00 0.37 0.46
-2.4: 0.84 0.08 0.40 0.00 0.00 0.33 0.51
-2.2: 0.92 0.06 0.45 0.00 0.00 0.45 0.47
-2.0: 0.85 0.04 0.44 0.00 0.00 0.43 0.42
-1.8: 1.00 0.03 0.54 0.00 0.00 0.53 0.47
-1.6: 1.25 0.03 0.69 0.00 0.00 0.61 0.64
-1.4: 1.38 0.03 0.80 0.00 0.00 0.63 0.75
-1.2: 1.37 0.03 0.82 0.00 0.00 0.67 0.70
-1.0: 1.50 0.03 0.92 0.00 0.00 0.84 0.66
-0.8: 1.41 0.03 0.88 0.00 0.00 0.74 0.68
-0.6: 1.42 0.03 0.91 0.00 0.00 0.71 0.71
-0.4: 1.11 0.05 0.71 0.00 0.00 0.58 0.53
-0.2: 0.57 0.07 0.34 0.00 0.00 0.48 0.08
0.0: 0.09 0.01 0.05 0.00 0.00 0.09 0.00
1.0: 0.06 0.04 0.00 0.00 0.00 0.00 0.06
1.2: 0.69 0.55 0.05 0.00 0.00 0.00 0.69
1.4: 0.64 0.50 0.05 0.00 0.00 0.00 0.64
1.6: 0.05 0.04 0.01 0.00 0.00 0.00 0.05
1.8: 0.20 0.13 0.04 0.00 0.00 0.00 0.20
2.0: 0.46 0.26 0.11 0.01 0.00 0.02 0.44
2.2: 0.52 0.18 0.17 0.05 0.00 0.12 0.40
2.4: 0.22 0.02 0.09 0.04 0.00 0.09 0.14
2.6: 0.01 0.00 0.00 0.00 0.00 0.00 0.01
5.4: 0.03 0.00 0.00 0.00 0.00 0.03 0.00
5.6: 0.15 0.00 0.02 0.00 0.02 0.12 0.03
5.8: 0.42 0.00 0.06 0.00 0.08 0.29 0.13
6.0: 0.55 0.00 0.08 0.00 0.12 0.32 0.23

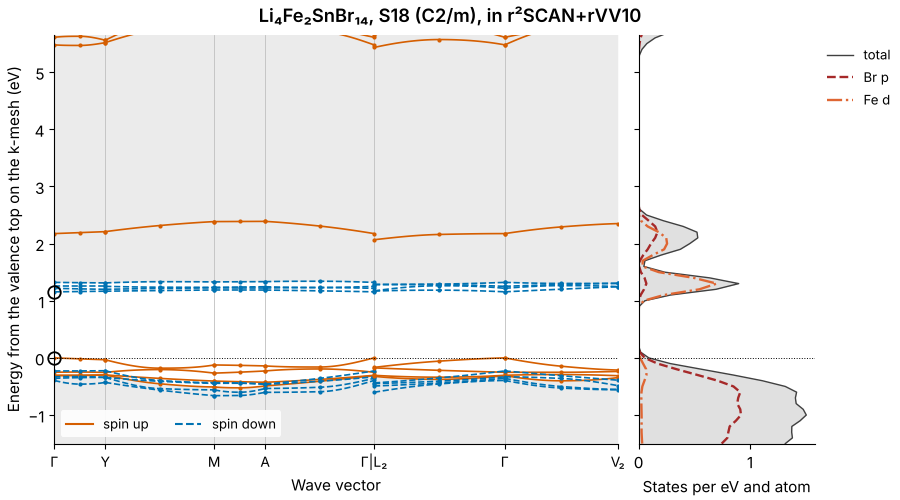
Bands and density of states of S18, in its cell of 21 atoms. The gap is 1.16 eV and between opposite spins. The valence top lies at Γ with most weight on Br p, and the conduction bottom at Γ with most on Fe d. Dots are calculated levels and lines join them in order of energy; only 8 bands round the valence top were kept for each spin, and any others lie in the grey areas. Rings mark the band edges.

S184, an ordered state, has 42 atoms in the cell that was calculated.
Relaxed:
P1; a 6.562, b 6.580, c 28.603, α 83.6, β 86.4, γ 71.6
Li 0.495 0.187 0.847
Li 0.529 0.311 0.581
Li 0.988 0.157 0.912
Li 0.022 0.280 0.647
Li 0.042 0.428 0.378
Li 0.971 0.092 0.050
Li 0.544 0.378 0.443
Li 0.473 0.045 0.115
Fe 0.513 0.252 0.708
Fe 0.003 0.216 0.785
Fe 0.918 0.005 0.171
Fe 0.597 0.463 0.322
Sn 0.480 0.123 0.981
Sn 0.037 0.345 0.512
Br 0.268 0.070 0.577
Br 0.249 0.398 0.916
Br 0.725 0.913 0.915
Br 0.255 0.449 0.777
Br 0.754 0.991 0.777
Br 0.291 0.522 0.651
Br 0.749 0.035 0.650
Br 0.728 0.364 0.981
Br 0.788 0.105 0.512
Br 0.767 0.433 0.843
Br 0.225 0.945 0.842
Br 0.763 0.477 0.717
Br 0.262 0.019 0.716
Br 0.791 0.555 0.579
Br 0.713 0.847 0.046
Br 0.802 0.622 0.447
Br 0.282 0.138 0.445
Br 0.678 0.809 0.186
Br 0.450 0.378 0.260
Br 0.722 0.311 0.121
Br 0.199 0.812 0.120
Br 0.285 0.585 0.512
Br 0.231 0.884 0.981
Br 0.317 0.658 0.373
Br 0.793 0.159 0.373
Br 0.066 0.090 0.233
Br 0.838 0.660 0.307
Br 0.234 0.332 0.048
Li has 5 or 6 Br at 2.59–2.78 Å; Fe has 4 or 6 Br at 2.28–2.69 Å; Sn has 6 Br at 2.60–2.64 Å.
By those neighbours, the Li polyhedra share edges with one another and form chains; the Fe polyhedra share edges with one another and form isolated groups and chains; no two Sn share an anion. All the bonds between cations and anions together form chains.
Volume 27.72 Å³/atom. Energy +10.7 meV/atom above DFT's lowest, where the learned potential had +11.5 above its own lowest of these.
On the final k-mesh, 4×4×1, the largest force is 0.042 eV/Å.
The gap is 0.91 eV, and the smallest direct one 1.32 eV.
The valence top lies at k = (0.000, 0.000, 0.000) in the calculated cell's axes in the up spin, and is, by the weights at the k-mesh's own edge, 80% Br p and 18% Fe d. Its inverse masses along x, y and z are 0.92, 0.49 and 0.00 per electron mass.
The conduction bottom lies at k = (0.000, 0.000, 0.000) in the calculated cell's axes in the down spin, and is, by the weights at the k-mesh's own edge, 93% Fe d and 5% Br p. Its inverse masses along x, y and z are 0.42, 0.08 and 0.00 per electron mass.
The net moment's size is 20.00 μB for the 42 atoms, with Fe 3.81 to 3.89 and Br 0.00 to 0.24 in the atoms' spheres.
The relaxation and the bands in r²SCAN+rVV10 took 219.25 CPU core-hours.

S20, an ordered state, has 42 atoms in the cell that was calculated.
Its relaxation, from the learned potential's structure, with the volume in Å³/atom, the pressure in GPa, the largest force in eV/Å and the energy in meV/atom above the last step's:
25.316 +0.94 0.265 +1.88
25.825 +0.49 0.247 +1.04
26.311 -0.13 1.003 +17.59
25.872 -0.98 0.405 +6.11
25.917 +0.01 0.057 +0.03
25.884 -0.04 0.034 0.00
Relaxed:
P-1; a 6.521, b 13.740, c 13.745, α 112.4, β 94.5, γ 103.7
Li 2i 0.005 0.754 0.749
Li 2i 0.576 0.894 0.749
Li 2i 0.142 0.539 0.250
Li 2i 0.711 0.680 0.252
Fe 2i 0.860 0.974 0.251
Fe 2i 0.722 0.189 0.750
Sn 2i 0.568 0.392 0.250
Br 2i 0.710 0.799 0.871
Br 2i 0.868 0.091 0.865
Br 2i 0.723 0.046 0.129
Br 2i 0.151 0.659 0.871
Br 2i 0.568 0.519 0.872
Br 2i 0.120 0.149 0.372
Br 2i 0.569 0.780 0.136
Br 2i 0.846 0.584 0.372
Br 2i 0.006 0.878 0.366
Br 2i 0.585 0.260 0.628
Br 2i 0.287 0.444 0.370
Br 2i 0.705 0.304 0.372
Br 2i 0.982 0.363 0.871
Br 2i 0.430 0.994 0.634
Li has 6 Br at 2.68–2.74 Å; Fe has 6 Br at 2.45–2.68 Å; Sn has 6 Br at 2.61–2.63 Å.
By those neighbours, the Li polyhedra share edges with one another and form chains; the Fe polyhedra share edges with one another and form chains; no two Sn share an anion. All the bonds between cations and anions together form sheets.

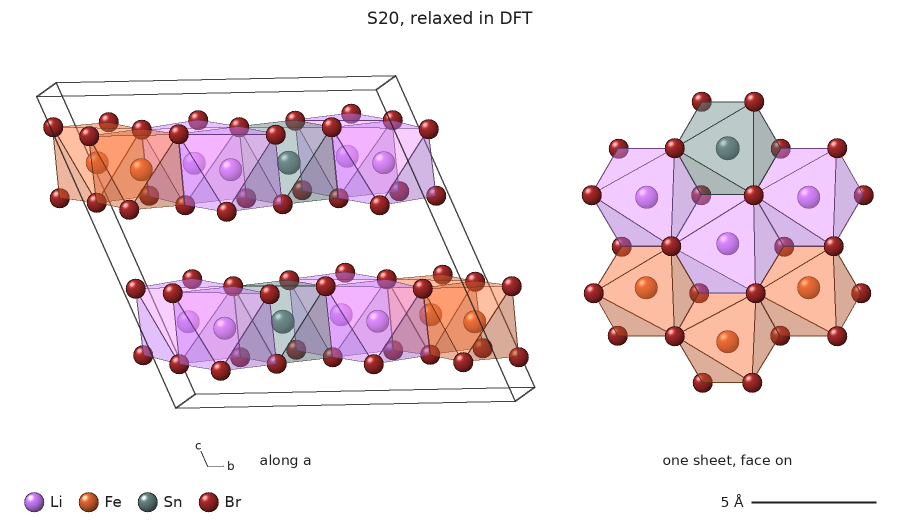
S20, relaxed in DFT, seen along a (left) and as one sheet, face on (right), with its conventional cell outlined. Polyhedra are drawn round Li, Fe and Sn.

Volume 25.88 Å³/atom. Energy +0.8 meV/atom above DFT's lowest, where the learned potential had +0.8 above its own lowest of these.
On the final k-mesh, 4×2×2, the largest force is 0.040 eV/Å.
The gap is 1.13 eV, and the smallest direct one 1.39 eV.
The valence top lies at k = (0.000, 0.500, 0.000) in the calculated cell's axes in the up spin, and is, by the weights at the k-mesh's own edge, 81% Br p and 18% Fe d. Its inverse masses along x, y and z are 0.46, 0.87 and 0.67 per electron mass.
The conduction bottom lies at k = (0.000, 0.000, 0.000) in the calculated cell's axes in the down spin, and is, by the weights at the k-mesh's own edge, 94% Fe d and 5% Br p. Its inverse masses along x, y and z are 0.50, 0.10 and 0.12 per electron mass.
The net moment's size is 20.00 μB for the 42 atoms, with Fe 3.89 and Br 0.00 to 0.20 in the atoms' spheres.
The relaxation and the bands in r²SCAN+rVV10 took 133.82 CPU core-hours.
The density of states per eV and atom, smeared by 0.1 eV, against the energy in eV from the valence top. An orbital's share counts only what lies in the atoms' spheres. Energies with no states are left out. Columns: total, Fe d, Br p, Br d, Sn s, Sn p, up, down.
-7.0: 0.05 0.00 0.01 0.00 0.01 0.00 0.02 0.02
-6.8: 0.37 0.00 0.07 0.00 0.10 0.00 0.18 0.18
-6.6: 0.07 0.00 0.01 0.00 0.02 0.00 0.03 0.04
-5.4: 0.01 0.00 0.00 0.00 0.00 0.00 0.01 0.00
-5.2: 0.37 0.26 0.04 0.00 0.00 0.00 0.37 0.00
-5.0: 0.99 0.72 0.09 0.00 0.00 0.00 0.99 0.00
-4.8: 0.89 0.71 0.06 0.00 0.00 0.00 0.89 0.00
-4.6: 0.12 0.10 0.01 0.00 0.00 0.00 0.12 0.00
-4.4: 0.10 0.02 0.03 0.00 0.00 0.00 0.08 0.02
-4.2: 0.26 0.03 0.09 0.00 0.00 0.00 0.14 0.12
-4.0: 0.36 0.02 0.14 0.00 0.00 0.00 0.17 0.19
-3.8: 0.61 0.01 0.25 0.00 0.00 0.04 0.28 0.33
-3.6: 0.80 0.01 0.34 0.00 0.00 0.07 0.39 0.41
-3.4: 0.50 0.01 0.22 0.00 0.00 0.03 0.27 0.23
-3.2: 0.64 0.02 0.29 0.00 0.00 0.01 0.27 0.37
-3.0: 0.85 0.04 0.39 0.00 0.00 0.00 0.29 0.56
-2.8: 0.90 0.05 0.41 0.00 0.00 0.00 0.42 0.47
-2.6: 0.81 0.06 0.38 0.00 0.00 0.00 0.37 0.44
-2.4: 0.86 0.08 0.40 0.00 0.00 0.00 0.34 0.53
-2.2: 0.88 0.06 0.44 0.00 0.00 0.00 0.43 0.45
-2.0: 0.87 0.04 0.45 0.00 0.00 0.00 0.45 0.42
-1.8: 1.02 0.03 0.55 0.00 0.00 0.00 0.52 0.50
-1.6: 1.25 0.03 0.70 0.00 0.00 0.00 0.60 0.65
-1.4: 1.37 0.03 0.79 0.00 0.00 0.00 0.62 0.75
-1.2: 1.42 0.03 0.84 0.00 0.00 0.00 0.70 0.71
-1.0: 1.43 0.03 0.87 0.00 0.00 0.00 0.79 0.64
-0.8: 1.43 0.03 0.89 0.00 0.00 0.00 0.74 0.69
-0.6: 1.40 0.03 0.90 0.00 0.00 0.00 0.74 0.66
-0.4: 1.14 0.06 0.73 0.00 0.00 0.00 0.61 0.53
-0.2: 0.52 0.06 0.32 0.00 0.00 0.00 0.43 0.09
0.0: 0.08 0.01 0.05 0.00 0.00 0.00 0.08 0.00
1.0: 0.08 0.07 0.01 0.00 0.00 0.00 0.00 0.08
1.2: 0.78 0.61 0.06 0.00 0.00 0.00 0.00 0.78
1.4: 0.55 0.43 0.05 0.00 0.00 0.00 0.00 0.55
1.6: 0.04 0.03 0.00 0.00 0.00 0.00 0.00 0.04
1.8: 0.25 0.16 0.05 0.00 0.00 0.00 0.00 0.25
2.0: 0.46 0.26 0.11 0.00 0.01 0.00 0.02 0.44
2.2: 0.49 0.15 0.16 0.01 0.05 0.00 0.13 0.36
2.4: 0.21 0.01 0.09 0.00 0.04 0.00 0.09 0.12
2.6: 0.01 0.00 0.00 0.00 0.00 0.00 0.00 0.01
5.4: 0.02 0.00 0.00 0.00 0.00 0.00 0.02 0.00
5.6: 0.17 0.00 0.02 0.01 0.00 0.02 0.16 0.02
5.8: 0.42 0.00 0.06 0.03 0.00 0.07 0.27 0.15
6.0: 0.56 0.00 0.08 0.03 0.00 0.13 0.33 0.23
6.2: 0.54 0.00 0.08 0.03 0.00 0.15 0.29 0.25
6.4: 0.23 0.00 0.04 0.02 0.00 0.06 0.12 0.11
6.6: 0.15 0.00 0.02 0.01 0.00 0.01 0.01 0.14
6.8: 0.16 0.00 0.02 0.01 0.00 0.00 0.00 0.16
7.0: 0.18 0.00 0.02 0.01 0.00 0.00 0.05 0.12
7.2: 0.24 0.00 0.02 0.02 0.00 0.00 0.18 0.06
7.4: 0.41 0.00 0.03 0.03 0.00 0.01 0.23 0.18
7.6: 0.53 0.00 0.03 0.04 0.00 0.01 0.30 0.24
7.8: 0.69 0.00 0.04 0.06 0.00 0.01 0.37 0.33
8.0: 0.82 0.00 0.05 0.08 0.00 0.01 0.42 0.40
8.2: 0.91 0.01 0.06 0.09 0.00 0.01 0.45 0.46
8.4: 0.80 0.01 0.06 0.09 0.00 0.01 0.37 0.43
8.6: 0.70 0.00 0.05 0.08 0.00 0.01 0.36 0.34
8.8: 0.70 0.00 0.06 0.08 0.00 0.01 0.35 0.35
9.0: 0.61 0.00 0.05 0.07 0.00 0.01 0.28 0.33

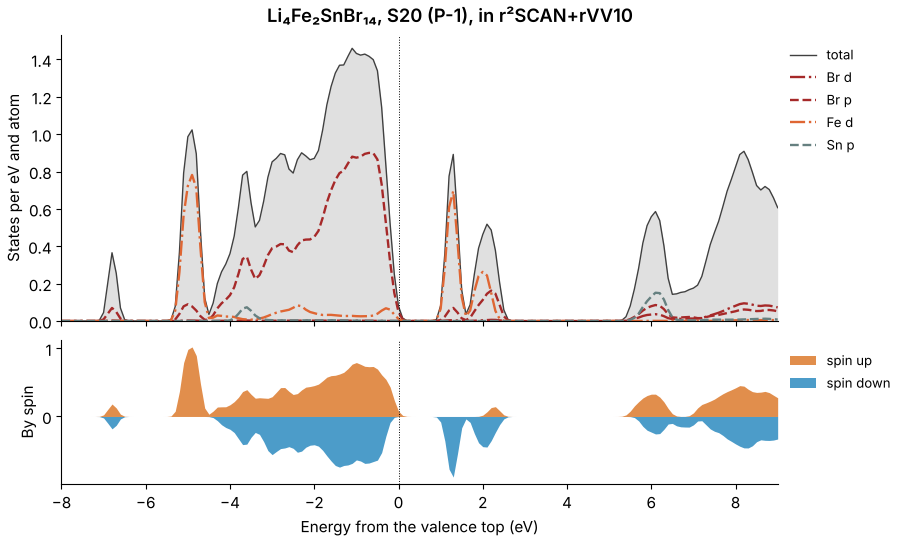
Density of states of S20, smeared by 0.1 eV. The gap on the k-mesh is 1.13 eV. The valence top has most weight on Br p, and the conduction bottom on Fe d. No bands along a path were calculated for this cell of 42 atoms.

S212, an ordered state, has 21 atoms in the cell that was calculated.
Its relaxation, from the learned potential's structure, with the volume in Å³/atom, the pressure in GPa, the largest force in eV/Å and the energy in meV/atom above the last step's:
27.316 +0.61 0.285 +1.54
27.865 +0.36 0.278 +1.18
27.806 +0.02 0.015 0.00
Relaxed:
P-1; a 6.802, b 7.396, c 13.400, α 91.6, β 103.5, γ 115.7
Li 2i 0.900 0.077 0.711
Li 2i 0.461 0.052 0.861
Fe 2i 0.645 0.808 0.383
Sn 1a 0.000 0.000 0.000
Br 2i 0.847 0.122 0.329
Br 2i 0.858 0.633 0.380
Br 2i 0.577 0.806 0.545
Br 2i 0.669 0.821 0.828
Br 2i 0.192 0.774 0.962
Br 2i 0.764 0.731 0.103
Br 2i 0.704 0.335 0.748
Li has 6 Br at 2.61–2.85 Å; Fe has 4 Br at 2.32–2.37 Å; Sn has 6 Br at 2.62–2.64 Å.
By those neighbours, the Li polyhedra share edges with one another and form chains; no two Fe share an anion; no two Sn share an anion. All the bonds between cations and anions together form sheets.

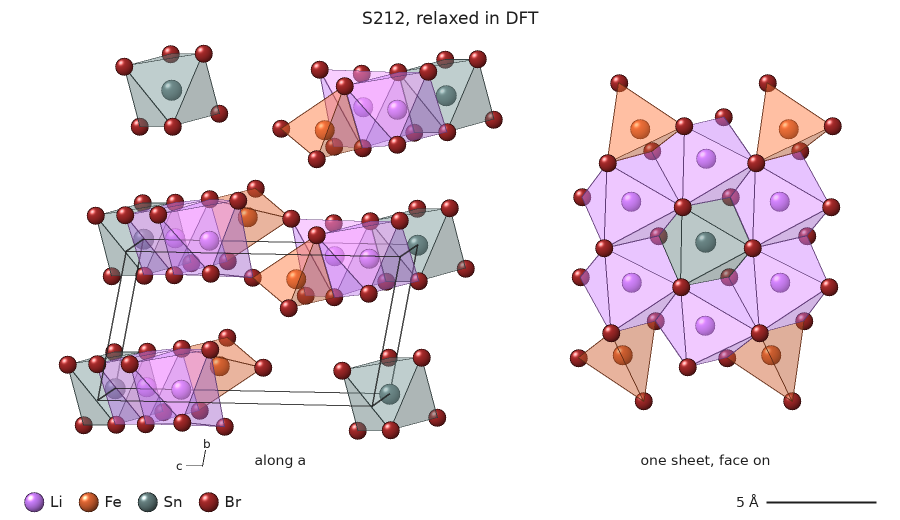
S212, relaxed in DFT, seen along a (left) and as one sheet, face on (right), with its conventional cell outlined. Polyhedra are drawn round Li, Fe and Sn.

Volume 27.81 Å³/atom. Energy +6.8 meV/atom above DFT's lowest, where the learned potential had +12.2 above its own lowest of these.
On the final k-mesh, 4×4×2, the largest force is 0.017 eV/Å.
The gap is 1.54 eV, and the smallest direct one 1.74 eV.
The valence top lies at X in the up spin, and is, by the weights at the k-mesh's own edge, 86% Br p and 13% Fe d. Its inverse masses along x, y and z are 0.89, 0.49 and 0.04 per electron mass.
The conduction bottom lies at X in the down spin, and is, by the weights at the k-mesh's own edge, 92% Fe d and 7% Br p. Its inverse masses along x, y and z are 0.22, 0.26 and 0.03 per electron mass.
The net moment's size is 10.00 μB for the 21 atoms, with Fe 3.81 and Br 0.00 to 0.20 in the atoms' spheres.
The relaxation and the bands in r²SCAN+rVV10 took 29.47 CPU core-hours.
The bands nearest the valence top, in eV from it, for the up spin:
Γ: -0.19 -0.15 -0.12 0.00 2.09 5.42 5.64 5.83
X: -0.41 -0.17 -0.13 0.00 2.12 5.47 5.70 5.91
Y: -0.47 -0.27 -0.24 -0.10 2.24 5.65 6.10 6.40
Z: -0.39 -0.37 -0.21 -0.14 2.11 5.84 5.86 6.06
R: -0.43 -0.41 -0.31 -0.28 2.16 5.72 5.95 6.24
T: -0.48 -0.47 -0.32 -0.30 2.15 5.72 5.95 6.24
U: -0.42 -0.39 -0.18 -0.15 2.12 5.81 5.85 6.09
V: -0.56 -0.38 -0.26 -0.10 2.24 5.71 6.05 6.38
0.5 of the way from Γ to X: -0.29 -0.17 -0.13 0.00 2.10 5.44 5.66 5.85
0.5 of the way from Y to Γ: -0.39 -0.26 -0.22 -0.06 2.18 5.58 5.96 6.01
0.5 of the way from Γ to Z: -0.35 -0.23 -0.19 -0.08 2.13 5.70 5.84 5.95
0.5 of the way from R to Γ: -0.39 -0.25 -0.23 -0.20 2.15 5.78 5.83 5.88
0.5 of the way from Γ to T: -0.39 -0.28 -0.22 -0.20 2.15 5.75 5.85 6.03
0.5 of the way from U to Γ: -0.31 -0.24 -0.17 -0.08 2.13 5.69 5.73 6.05
0.5 of the way from Γ to V: -0.39 -0.29 -0.23 -0.06 2.18 5.66 5.86 5.99
The bands nearest the valence top, in eV from it, for the down spin:
Γ: -0.62 -0.53 -0.45 -0.21 1.54 1.68 1.69 1.75
X: -0.65 -0.56 -0.50 -0.20 1.54 1.69 1.69 1.75
Y: -0.66 -0.63 -0.52 -0.44 1.63 1.66 1.70 1.72
Z: -0.71 -0.65 -0.51 -0.29 1.65 1.67 1.71 1.77
R: -0.74 -0.65 -0.58 -0.34 1.65 1.68 1.69 1.82
T: -0.74 -0.61 -0.54 -0.34 1.65 1.68 1.69 1.85
U: -0.70 -0.67 -0.65 -0.29 1.65 1.67 1.71 1.78
V: -0.65 -0.61 -0.55 -0.38 1.62 1.65 1.71 1.73
0.5 of the way from Γ to X: -0.62 -0.54 -0.48 -0.21 1.54 1.68 1.69 1.75
0.5 of the way from Y to Γ: -0.66 -0.58 -0.50 -0.33 1.59 1.66 1.70 1.74
0.5 of the way from Γ to Z: -0.63 -0.63 -0.54 -0.26 1.57 1.67 1.70 1.77
0.5 of the way from R to Γ: -0.67 -0.59 -0.52 -0.31 1.61 1.66 1.69 1.79
0.5 of the way from Γ to T: -0.66 -0.60 -0.49 -0.31 1.61 1.66 1.69 1.79
0.5 of the way from U to Γ: -0.64 -0.60 -0.59 -0.26 1.57 1.67 1.71 1.77
0.5 of the way from Γ to V: -0.66 -0.59 -0.54 -0.30 1.59 1.65 1.70 1.75
The density of states per eV and atom, smeared by 0.1 eV, against the energy in eV from the valence top. An orbital's share counts only what lies in the atoms' spheres. Energies with no states are left out. Columns: total, Fe d, Br p, Sn s, Sn p, up, down.
-7.0: 0.12 0.00 0.02 0.03 0.00 0.06 0.06
-6.8: 0.33 0.00 0.06 0.09 0.00 0.16 0.17
-6.6: 0.02 0.00 0.00 0.01 0.00 0.01 0.01
-5.0: 0.01 0.01 0.00 0.00 0.00 0.01 0.00
-4.8: 0.48 0.33 0.06 0.00 0.00 0.48 0.00
-4.6: 1.31 0.95 0.14 0.00 0.00 1.31 0.00
-4.4: 0.56 0.43 0.04 0.00 0.00 0.56 0.00
-4.2: 0.04 0.01 0.01 0.00 0.00 0.04 0.00
-4.0: 0.29 0.02 0.11 0.00 0.01 0.24 0.05
-3.8: 0.71 0.01 0.30 0.00 0.04 0.35 0.36
-3.6: 0.91 0.01 0.39 0.00 0.08 0.41 0.50
-3.4: 0.41 0.00 0.18 0.00 0.03 0.14 0.27
-3.2: 0.08 0.00 0.04 0.00 0.00 0.04 0.04
-3.0: 0.61 0.02 0.28 0.00 0.00 0.26 0.34
-2.8: 1.14 0.05 0.54 0.00 0.00 0.46 0.68
-2.6: 1.13 0.06 0.54 0.00 0.00 0.47 0.66
-2.4: 0.93 0.06 0.45 0.00 0.00 0.33 0.60
-2.2: 1.01 0.07 0.49 0.00 0.00 0.42 0.59
-2.0: 1.00 0.07 0.50 0.00 0.00 0.44 0.55
-1.8: 1.12 0.06 0.58 0.00 0.00 0.53 0.59
-1.6: 1.25 0.05 0.68 0.00 0.00 0.63 0.61
-1.4: 1.39 0.05 0.79 0.00 0.00 0.75 0.64
-1.2: 1.43 0.05 0.84 0.00 0.00 0.76 0.67
-1.0: 1.54 0.05 0.92 0.00 0.00 0.81 0.73
-0.8: 1.84 0.06 1.13 0.00 0.00 0.93 0.91
-0.6: 1.38 0.06 0.85 0.00 0.00 0.74 0.64
-0.4: 0.73 0.06 0.44 0.00 0.00 0.50 0.23
-0.2: 0.51 0.05 0.31 0.00 0.00 0.41 0.10
0.0: 0.10 0.01 0.06 0.00 0.00 0.09 0.00
1.4: 0.03 0.02 0.00 0.00 0.00 0.00 0.03
1.6: 0.50 0.38 0.05 0.00 0.00 0.00 0.50
1.8: 0.70 0.49 0.09 0.00 0.00 0.00 0.70
2.0: 0.79 0.45 0.15 0.02 0.00 0.06 0.73
2.2: 0.69 0.24 0.20 0.06 0.00 0.17 0.52
2.4: 0.13 0.05 0.04 0.01 0.00 0.01 0.12
5.4: 0.02 0.00 0.00 0.00 0.00 0.01 0.00
5.6: 0.14 0.00 0.02 0.00 0.03 0.09 0.05
5.8: 0.48 0.00 0.06 0.00 0.13 0.26 0.22
6.0: 0.54 0.00 0.07 0.00 0.15 0.27 0.28

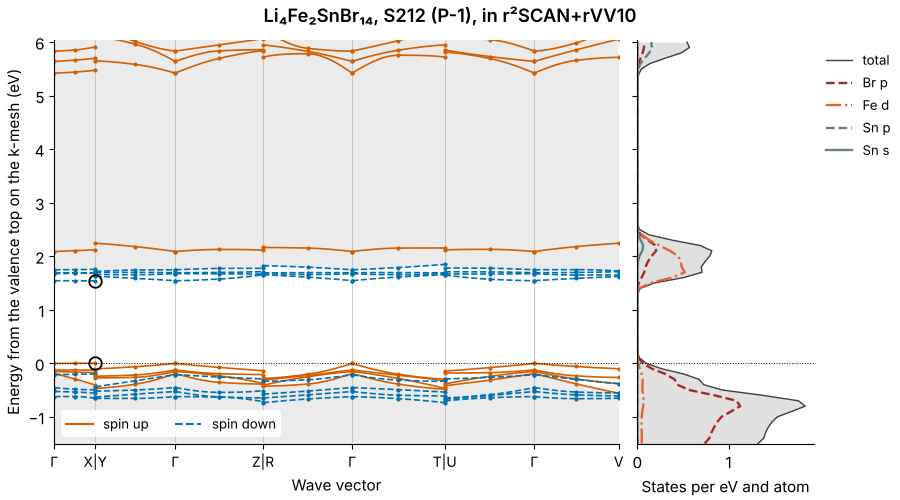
Bands and density of states of S212, in its cell of 21 atoms. The gap is 1.54 eV and between opposite spins. The valence top lies at X with most weight on Br p, and the conduction bottom at X with most on Fe d. Dots are calculated levels and lines join them in order of energy; only 8 bands round the valence top were kept for each spin, and any others lie in the grey areas. Rings mark the band edges.

S27, an ordered state, has 42 atoms in the cell that was calculated.
Its relaxation, from the learned potential's structure, with the volume in Å³/atom, the pressure in GPa, the largest force in eV/Å and the energy in meV/atom above the last step's:
25.306 +0.93 0.268 +1.78
25.816 +0.40 0.254 +1.08
26.208 -0.26 0.371 +3.09
25.593 -0.18 0.176 +1.13
25.833 +0.02 0.041 +0.02
25.772 +0.03 0.026 0.00
Relaxed:
P-1; a 6.513, b 13.211, c 13.735, α 71.3, β 76.3, γ 80.3
Li 2i 0.742 0.250 0.853
Li 2i 0.596 0.250 0.147
Li 2i 0.311 0.250 0.713
Li 2i 0.025 0.250 0.287
Fe 2i 0.459 0.250 0.419
Fe 2i 0.878 0.249 0.582
Sn 2i 0.169 0.250 0.000
Br 2i 0.052 0.372 0.825
Br 2i 0.657 0.628 0.739
Br 2i 0.187 0.365 0.532
Br 2i 0.867 0.128 0.035
Br 2i 0.087 0.630 0.894
Br 2i 0.638 0.370 0.671
Br 2i 0.576 0.872 0.106
Br 2i 0.287 0.128 0.175
Br 2i 0.415 0.867 0.402
Br 2i 0.249 0.634 0.597
Br 2i 0.852 0.865 0.532
Br 2i 0.995 0.128 0.740
Br 2i 0.302 0.872 0.670
Br 2i 0.471 0.371 0.965
Li has 6 Br at 2.67–2.73 Å; Fe has 6 Br at 2.45–2.69 Å; Sn has 6 Br at 2.61–2.63 Å.
By those neighbours, the Li polyhedra share edges with one another and form chains; the Fe polyhedra share edges with one another and form chains; no two Sn share an anion. All the bonds between cations and anions together form sheets.

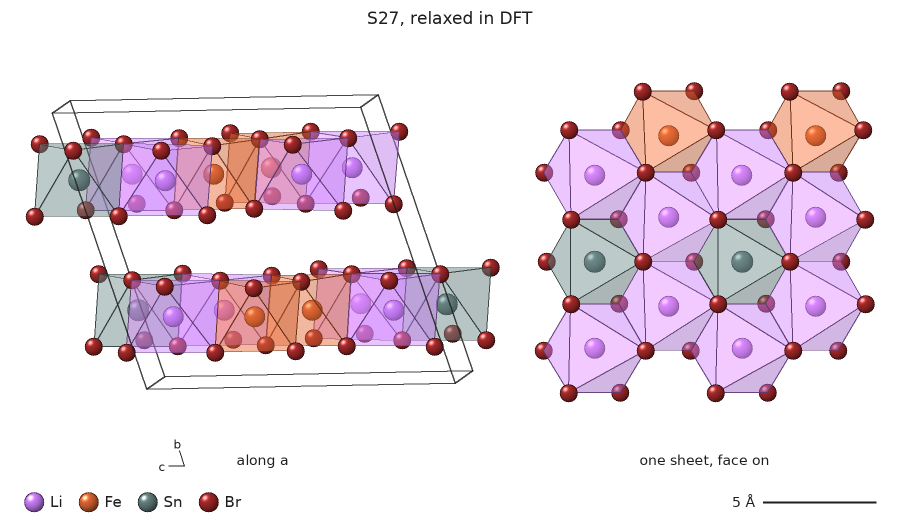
S27, relaxed in DFT, seen along a (left) and as one sheet, face on (right), with its conventional cell outlined. Polyhedra are drawn round Li, Fe and Sn.

Volume 25.77 Å³/atom. Energy +0.9 meV/atom above DFT's lowest, where the learned potential had +0.9 above its own lowest of these.
On the final k-mesh, 4×2×2, the largest force is 0.033 eV/Å.
The gap is 1.22 eV, and the smallest direct one 1.39 eV.
The valence top lies at k = (0.000, 0.000, 0.000) in the calculated cell's axes in the up spin, and is, by the weights at the k-mesh's own edge, 80% Br p and 20% Fe d. Its inverse masses along x, y and z are 0.09, 0.32 and 0.13 per electron mass.
The conduction bottom lies at k = (0.000, 0.000, 0.000) in the calculated cell's axes in the down spin, and is, by the weights at the k-mesh's own edge, 93% Fe d and 6% Br p. Its inverse masses along x, y and z are 0.30, 0.06 and 0.08 per electron mass.
The net moment's size is 20.00 μB for the 42 atoms, with Fe 3.89 and Br 0.01 to 0.19 in the atoms' spheres.
The relaxation and the bands in r²SCAN+rVV10 took 107.32 CPU core-hours.
The density of states per eV and atom, smeared by 0.1 eV, against the energy in eV from the valence top. An orbital's share counts only what lies in the atoms' spheres. Energies with no states are left out. Columns: total, Fe d, Br p, Br d, Sn s, Sn p, up, down.
-7.0: 0.01 0.00 0.00 0.00 0.00 0.00 0.01 0.00
-6.8: 0.27 0.00 0.05 0.00 0.07 0.00 0.14 0.14
-6.6: 0.18 0.00 0.04 0.00 0.05 0.00 0.09 0.09
-5.2: 0.13 0.09 0.01 0.00 0.00 0.00 0.13 0.00
-5.0: 0.86 0.62 0.09 0.00 0.00 0.00 0.86 0.00
-4.8: 1.01 0.78 0.07 0.00 0.00 0.00 1.01 0.00
-4.6: 0.37 0.30 0.02 0.00 0.00 0.00 0.37 0.00
-4.4: 0.04 0.01 0.01 0.00 0.00 0.00 0.04 0.00
-4.2: 0.22 0.03 0.08 0.00 0.00 0.00 0.15 0.08
-4.0: 0.34 0.03 0.13 0.00 0.00 0.00 0.16 0.18
-3.8: 0.50 0.02 0.20 0.00 0.00 0.02 0.24 0.26
-3.6: 0.78 0.01 0.33 0.00 0.00 0.07 0.37 0.40
-3.4: 0.61 0.01 0.27 0.00 0.00 0.05 0.32 0.30
-3.2: 0.56 0.02 0.25 0.00 0.00 0.01 0.26 0.30
-3.0: 0.77 0.03 0.35 0.00 0.00 0.00 0.27 0.50
-2.8: 0.92 0.05 0.42 0.00 0.00 0.00 0.39 0.53
-2.6: 0.90 0.06 0.42 0.00 0.00 0.00 0.43 0.47
-2.4: 0.77 0.07 0.36 0.00 0.00 0.00 0.31 0.46
-2.2: 0.87 0.07 0.42 0.00 0.00 0.00 0.40 0.47
-2.0: 0.88 0.05 0.45 0.00 0.00 0.00 0.44 0.44
-1.8: 0.99 0.04 0.53 0.00 0.00 0.00 0.52 0.47
-1.6: 1.19 0.03 0.66 0.00 0.00 0.00 0.57 0.62
-1.4: 1.31 0.03 0.75 0.00 0.00 0.00 0.60 0.70
-1.2: 1.31 0.03 0.77 0.00 0.00 0.00 0.64 0.67
-1.0: 1.44 0.03 0.87 0.00 0.00 0.00 0.76 0.68
-0.8: 1.40 0.02 0.87 0.00 0.00 0.00 0.72 0.68
-0.6: 1.47 0.03 0.94 0.00 0.00 0.00 0.79 0.69
-0.4: 1.32 0.04 0.85 0.00 0.00 0.00 0.69 0.62
-0.2: 0.73 0.07 0.45 0.00 0.00 0.00 0.50 0.22
0.0: 0.20 0.03 0.12 0.00 0.00 0.00 0.19 0.01
0.2: 0.01 0.00 0.00 0.00 0.00 0.00 0.01 0.00
1.0: 0.02 0.01 0.00 0.00 0.00 0.00 0.00 0.02
1.2: 0.47 0.37 0.03 0.00 0.00 0.00 0.00 0.47
1.4: 0.83 0.65 0.07 0.00 0.00 0.00 0.00 0.83
1.6: 0.12 0.09 0.01 0.00 0.00 0.00 0.00 0.12
1.8: 0.12 0.07 0.02 0.00 0.00 0.00 0.00 0.12
2.0: 0.40 0.24 0.09 0.00 0.00 0.00 0.00 0.39
2.2: 0.52 0.24 0.15 0.01 0.03 0.00 0.08 0.45
2.4: 0.37 0.04 0.15 0.01 0.06 0.00 0.15 0.22
2.6: 0.03 0.00 0.01 0.00 0.01 0.00 0.01 0.02
5.4: 0.01 0.00 0.00 0.00 0.00 0.00 0.01 0.00
5.6: 0.09 0.00 0.01 0.01 0.00 0.01 0.09 0.00
5.8: 0.31 0.00 0.04 0.02 0.00 0.04 0.24 0.07
6.0: 0.57 0.00 0.08 0.04 0.00 0.13 0.32 0.25
6.2: 0.58 0.00 0.09 0.04 0.00 0.15 0.31 0.27
6.4: 0.34 0.00 0.05 0.02 0.00 0.09 0.20 0.13
6.6: 0.10 0.00 0.01 0.01 0.00 0.01 0.02 0.08
6.8: 0.19 0.00 0.02 0.02 0.00 0.01 0.00 0.18
7.0: 0.17 0.00 0.02 0.01 0.00 0.00 0.02 0.15
7.2: 0.21 0.00 0.02 0.02 0.00 0.00 0.14 0.06
7.4: 0.38 0.00 0.02 0.03 0.00 0.01 0.23 0.15
7.6: 0.48 0.00 0.03 0.04 0.00 0.01 0.23 0.24
7.8: 0.58 0.00 0.04 0.05 0.00 0.01 0.33 0.25
8.0: 0.79 0.00 0.05 0.08 0.00 0.01 0.41 0.38
8.2: 0.85 0.00 0.05 0.09 0.00 0.01 0.40 0.44
8.4: 0.79 0.00 0.06 0.09 0.00 0.01 0.39 0.40
8.6: 0.74 0.00 0.05 0.08 0.00 0.01 0.37 0.36
8.8: 0.74 0.00 0.06 0.09 0.00 0.01 0.37 0.37
9.0: 0.68 0.00 0.06 0.08 0.00 0.01 0.34 0.34

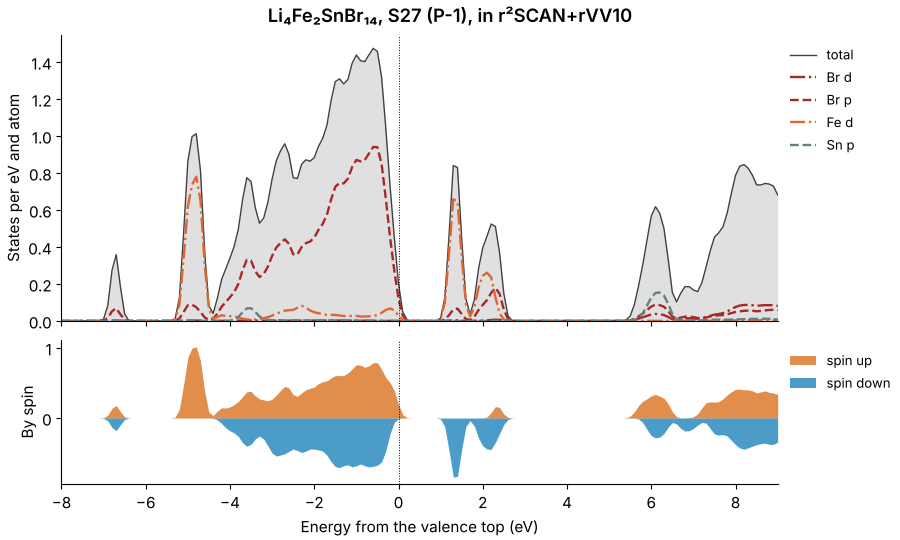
Density of states of S27, smeared by 0.1 eV. The gap on the k-mesh is 1.22 eV. The valence top has most weight on Br p, and the conduction bottom on Fe d. No bands along a path were calculated for this cell of 42 atoms.

S270, an ordered state, has 21 atoms in the cell that was calculated.
Relaxed:
P1; a 6.678, b 6.755, c 13.400, α 99.4, β 102.0, γ 98.1
Li 0.737 0.878 0.699
Li 0.336 0.128 0.280
Li 0.887 0.431 0.850
Li 0.192 0.566 0.133
Fe 0.543 0.741 0.376
Fe 0.263 0.251 0.620
Sn 0.035 0.998 0.990
Br 0.181 0.765 0.327
Br 0.704 0.064 0.366
Br 0.933 0.236 0.662
Br 0.354 0.931 0.614
Br 0.755 0.659 0.521
Br 0.234 0.336 0.456
Br 0.077 0.784 0.816
Br 0.237 0.333 0.954
Br 0.835 0.664 0.028
Br 0.382 0.919 0.092
Br 0.689 0.079 0.885
Br 0.508 0.503 0.746
Br 0.987 0.210 0.164
Br 0.563 0.489 0.235
Li has 6 Br at 2.62–3.00 Å; Fe has 4 Br at 2.32–2.40 Å; Sn has 6 Br at 2.61–2.63 Å.
By those neighbours, the Li polyhedra share edges with one another and form chains; no two Fe share an anion; no two Sn share an anion. All the bonds between cations and anions together form a three-dimensional network.
Volume 27.31 Å³/atom. Energy +8.8 meV/atom above DFT's lowest, where the learned potential had +14.5 above its own lowest of these.
On the final k-mesh, 4×4×2, the largest force is 0.023 eV/Å.
The gap is 1.53 eV, and the smallest direct one 1.77 eV.
The valence top lies at Γ in the up spin, and is, by the weights at the k-mesh's own edge, 85% Br p and 14% Fe d. Its inverse masses along x, y and z are 0.73, 0.77 and 0.23 per electron mass.
The conduction bottom lies at Z in the down spin, and is, by the weights at the k-mesh's own edge, 90% Fe d and 8% Br p. Its inverse masses along x, y and z are 0.12, 0.08 and 0.02 per electron mass.
The net moment's size is 10.00 μB for the 21 atoms, with Fe 3.81 to 3.82 and Br 0.00 to 0.21 in the atoms' spheres.
The relaxation and the bands in r²SCAN+rVV10 took 18.3 CPU core-hours.

S271, an ordered state, has 21 atoms in the cell that was calculated.
Relaxed:
P-1; a 6.726, b 7.156, c 13.174, α 105.6, β 103.5, γ 90.5
Li 2i 0.062 0.202 0.633
Li 2i 0.634 0.394 0.779
Fe 2i 0.227 0.588 0.865
Sn 1f 0.500 0.000 0.500
Br 2i 0.377 0.346 0.573
Br 2i 0.517 0.750 0.850
Br 2i 0.057 0.437 0.286
Br 2i 0.247 0.957 0.310
Br 2i 0.209 0.849 0.564
Br 2i 0.308 0.260 0.843
Br 2i 0.864 0.260 0.976
Li has 6 Br at 2.66–3.09 Å; Fe has 4 Br at 2.31–2.38 Å; Sn has 6 Br at 2.62–2.63 Å.
By those neighbours, the Li polyhedra share edges with one another and form chains; no two Fe share an anion; no two Sn share an anion. All the bonds between cations and anions together form sheets.
Volume 28.19 Å³/atom. Energy +9.9 meV/atom above DFT's lowest, where the learned potential had +14.6 above its own lowest of these.
On the final k-mesh, 4×4×2, the largest force is 0.025 eV/Å.
The gap is 1.62 eV, and the smallest direct one 1.90 eV.
The valence top lies at Γ in the up spin, and is, by the weights at the k-mesh's own edge, 85% Br p and 14% Fe d. Its inverse masses along x, y and z are 1.22, 0.45 and 0.08 per electron mass.
The conduction bottom lies at U_2 in the down spin, and is, by the weights at the k-mesh's own edge, 91% Fe d and 8% Br p. Its inverse masses along x, y and z are 0.21, 0.08 and 0.02 per electron mass.
The net moment's size is 10.00 μB for the 21 atoms, with Fe 3.81 and Br 0.00 to 0.21 in the atoms' spheres.
The relaxation and the bands in r²SCAN+rVV10 took 22.5 CPU core-hours.

S327, an ordered state, has 21 atoms in the cell that was calculated.
Relaxed:
P-1; a 6.681, b 7.633, c 13.023, α 105.6, β 95.0, γ 108.6
Li 2i 0.193 0.416 0.773
Li 2i 0.597 0.210 0.634
Fe 2i 0.274 0.394 0.133
Sn 1b 0.000 0.000 0.500
Br 2i 0.018 0.252 0.977
Br 2i 0.500 0.281 0.843
Br 2i 0.489 0.771 0.854
Br 2i 0.886 0.056 0.690
Br 2i 0.280 0.856 0.564
Br 2i 0.298 0.350 0.572
Br 2i 0.099 0.429 0.285
Li has 5 or 6 Br at 2.66–2.80 Å; Fe has 4 Br at 2.30–2.38 Å; Sn has 6 Br at 2.62–2.63 Å.
By those neighbours, the Li polyhedra share edges with one another and form chains; no two Fe share an anion; no two Sn share an anion. All the bonds between cations and anions together form chains.
Volume 28.35 Å³/atom. Energy +10.8 meV/atom above DFT's lowest, where the learned potential had +15.4 above its own lowest of these.
On the final k-mesh, 4×4×2, the largest force is 0.024 eV/Å.
The gap is 1.61 eV, and the smallest direct one 1.91 eV.
The valence top lies at V in the up spin, and is, by the weights at the k-mesh's own edge, 85% Br p and 14% Fe d. Its inverse masses along x, y and z are 0.28, 1.20 and 0.07 per electron mass.
The conduction bottom lies at Y in the down spin, and is, by the weights at the k-mesh's own edge, 92% Fe d and 7% Br p. Its inverse masses along x, y and z are 0.23, 0.22 and 0.04 per electron mass.
The net moment's size is 10.00 μB for the 21 atoms, with Fe 3.81 and Br 0.00 to 0.22 in the atoms' spheres.
The relaxation and the bands in r²SCAN+rVV10 took 24.97 CPU core-hours.

S328, an ordered state of polymorph S327, has 21 atoms in the cell that was calculated.
Relaxed:
P-1; a 6.653, b 7.642, c 13.048, α 98.5, β 104.0, γ 107.8
Li 2i 0.072 0.341 0.768
Li 2i 0.537 0.420 0.634
Fe 2i 0.361 0.749 0.135
Sn 1g 0.000 0.500 0.500
Br 2i 0.466 0.731 0.980
Br 2i 0.842 0.550 0.843
Br 2i 0.865 0.072 0.853
Br 2i 0.300 0.626 0.691
Br 2i 0.781 0.705 0.565
Br 2i 0.773 0.219 0.568
Br 2i 0.685 0.863 0.288
Li has 5 or 6 Br at 2.65–2.80 Å; Fe has 4 Br at 2.29–2.38 Å; Sn has 6 Br at 2.62–2.63 Å.
By those neighbours, the Li polyhedra share edges with one another and form chains; no two Fe share an anion; no two Sn share an anion. All the bonds between cations and anions together form chains.
Volume 28.33 Å³/atom. Energy +10.9 meV/atom above DFT's lowest, where the learned potential had +15.4 above its own lowest of these.
On the final k-mesh, 4×4×2, the largest force is 0.019 eV/Å.
The gap is 1.59 eV, and the smallest direct one 1.91 eV.
The valence top lies at V in the up spin, and is, by the weights at the k-mesh's own edge, 86% Br p and 14% Fe d. Its inverse masses along x, y and z are 0.28, 1.27 and 0.06 per electron mass.
The conduction bottom lies at Y in the down spin, and is, by the weights at the k-mesh's own edge, 92% Fe d and 7% Br p. Its inverse masses along x, y and z are 0.23, 0.22 and 0.05 per electron mass.
The net moment's size is 10.00 μB for the 21 atoms, with Fe 3.81 and Br 0.00 to 0.23 in the atoms' spheres.
The relaxation and the bands in r²SCAN+rVV10 took 26.38 CPU core-hours.

S439, an ordered state, has 42 atoms in the cell that was calculated.
Relaxed:
P1; a 6.533, b 13.242, c 13.732, α 104.0, β 103.7, γ 99.4
Li 0.603 0.999 0.458
Li 0.178 0.000 0.610
Li 0.313 0.998 0.884
Li 0.467 0.001 0.186
Li 0.656 0.497 0.891
Li 0.228 0.498 0.032
Li 0.377 0.499 0.326
Li 0.948 0.499 0.467
Fe 0.733 0.997 0.725
Fe 0.045 0.000 0.343
Fe 0.514 0.498 0.597
Fe 0.094 0.498 0.761
Sn 0.890 0.999 0.034
Sn 0.803 0.499 0.179
Br 0.878 0.878 0.423
Br 0.496 0.114 0.782
Br 0.453 0.876 0.575
Br 0.093 0.620 0.354
Br 0.999 0.884 0.716
Br 0.663 0.619 0.508
Br 0.599 0.877 0.858
Br 0.180 0.121 0.210
Br 0.241 0.379 0.439
Br 0.783 0.116 0.353
Br 0.790 0.382 0.581
Br 0.326 0.121 0.493
Br 0.285 0.885 0.286
Br 0.900 0.120 0.646
Br 0.945 0.378 0.850
Br 0.534 0.621 0.213
Br 0.513 0.376 0.004
Br 0.039 0.121 0.928
Br 0.073 0.378 0.145
Br 0.621 0.118 0.069
Br 0.654 0.378 0.285
Br 0.252 0.614 0.648
Br 0.154 0.877 0.999
Br 0.816 0.613 0.776
Br 0.739 0.878 0.141
Br 0.365 0.620 0.919
Br 0.353 0.383 0.710
Br 0.951 0.618 0.072
Li has 6 Br at 2.62–2.80 Å; Fe has 4 to 6 Br at 2.41–2.89 Å (uncounted ones from 2.90); Sn has 6 Br at 2.59–2.65 Å.
By those neighbours, the Li polyhedra share edges with one another and form chains and sheets; the Fe polyhedra share edges with one another and form isolated groups and chains; no two Sn share an anion. All the bonds between cations and anions together form sheets.
Volume 25.93 Å³/atom. Energy +9.1 meV/atom above DFT's lowest, where the learned potential had +18.1 above its own lowest of these.
On the final k-mesh, 4×2×2, the largest force is 0.041 eV/Å.
The gap is 1.16 eV, and the smallest direct one 1.39 eV.
The valence top lies at k = (0.250, 0.000, 0.000) in the calculated cell's axes in the up spin, and is, by the weights at the k-mesh's own edge, 78% Br p and 21% Fe d. Its inverse masses along x, y and z are 0.50, 0.38 and 0.10 per electron mass.
The conduction bottom lies at k = (0.000, 0.000, 0.000) in the calculated cell's axes in the down spin, and is, by the weights at the k-mesh's own edge, 93% Fe d and 6% Br p. Its inverse masses along x, y and z are 0.33, 0.08 and 0.04 per electron mass.
The net moment's size is 20.00 μB for the 42 atoms, with Fe 3.87 to 3.89 and Br 0.00 to 0.20 in the atoms' spheres.
The relaxation and the bands in r²SCAN+rVV10 took 270.13 CPU core-hours.

S481, an ordered state, has 42 atoms in the cell that was calculated.
Relaxed:
P1; a 7.554, b 11.990, c 13.513, α 106.4, β 91.3, γ 95.2
Li 0.132 0.039 0.280
Li 0.896 0.350 0.443
Li 0.823 0.766 0.132
Li 0.659 0.722 0.859
Li 0.624 0.566 0.286
Li 0.860 0.947 0.713
Li 0.319 0.271 0.127
Li 0.174 0.233 0.860
Fe 0.529 0.731 0.617
Fe 0.965 0.771 0.384
Fe 0.046 0.235 0.621
Fe 0.464 0.266 0.385
Sn 0.995 0.999 0.998
Sn 0.494 0.499 0.994
Br 0.321 0.192 0.672
Br 0.559 0.925 0.611
Br 0.185 0.304 0.322
Br 0.935 0.574 0.386
Br 0.419 0.611 0.455
Br 0.077 0.890 0.543
Br 0.333 0.504 0.170
Br 0.995 0.227 0.036
Br 0.497 0.270 0.962
Br 0.689 0.966 0.895
Br 0.798 0.534 0.107
Br 0.147 0.802 0.252
Br 0.163 0.995 0.830
Br 0.347 0.705 0.748
Br 0.815 0.701 0.674
Br 0.075 0.429 0.616
Br 0.682 0.804 0.328
Br 0.433 0.071 0.385
Br 0.921 0.128 0.454
Br 0.592 0.378 0.542
Br 0.830 0.004 0.169
Br 0.498 0.729 0.038
Br 0.996 0.772 0.962
Br 0.185 0.465 0.901
Br 0.302 0.036 0.105
Br 0.660 0.299 0.259
Br 0.667 0.495 0.832
Br 0.853 0.197 0.745
Li has 5 or 6 Br at 2.56–3.06 Å; Fe has 4 Br at 2.31–2.38 Å; Sn has 6 Br at 2.57–2.68 Å.
By those neighbours, the Li polyhedra share corners and edges with one another and form sheets; no two Fe share an anion; no two Sn share an anion. All the bonds between cations and anions together form a three-dimensional network.
Volume 27.80 Å³/atom. Energy +13.8 meV/atom above DFT's lowest, where the learned potential had +19.2 above its own lowest of these.
On the final k-mesh, 3×2×2, the largest force is 0.023 eV/Å.
The gap is 1.35 eV, and the smallest direct one 1.63 eV.
The valence top lies at k = (0.000, 0.000, 0.000) in the calculated cell's axes in the up spin, and is, by the weights at the k-mesh's own edge, 83% Br p and 16% Fe d. Its inverse masses along x, y and z are 0.45, 1.33 and 0.18 per electron mass.
The conduction bottom lies at k = (0.000, 0.000, 0.000) in the calculated cell's axes in the down spin, and is, by the weights at the k-mesh's own edge, 89% Fe d and 10% Br p. Its inverse masses along x, y and z are 0.07, 0.21 and 0.01 per electron mass.
The net moment's size is 20.00 μB for the 42 atoms, with Fe 3.81 and Br 0.00 to 0.21 in the atoms' spheres.
The relaxation and the bands in r²SCAN+rVV10 took 69.78 CPU core-hours.

S72, an ordered state, has 21 atoms in the cell that was calculated.
Its relaxation, from the learned potential's structure, with the volume in Å³/atom, the pressure in GPa, the largest force in eV/Å and the energy in meV/atom above the last step's:
25.757 +0.89 0.269 +1.85
26.276 +0.52 0.255 +1.28
26.248 -0.08 0.071 +0.21
26.257 +0.06 0.059 +0.12
26.293 +0.09 0.043 +0.08
26.270 +0.04 0.021 0.00
Relaxed:
P-1; a 6.426, b 6.520, c 13.690, α 76.6, β 81.7, γ 86.1
Li 2i 0.503 0.644 0.213
Li 2i 0.504 0.073 0.353
Fe 2i 0.497 0.210 0.082
Sn 1h 0.500 0.500 0.500
Br 2i 0.266 0.416 0.373
Br 2i 0.738 0.999 0.780
Br 2i 0.258 0.276 0.655
Br 2i 0.726 0.885 0.050
Br 2i 0.260 0.835 0.514
Br 2i 0.728 0.450 0.921
Br 2i 0.262 0.707 0.811
Li has 6 Br at 2.67–2.72 Å; Fe has 6 Br at 2.45–2.69 Å; Sn has 6 Br at 2.61–2.64 Å.
By those neighbours, the Li polyhedra share edges with one another and form chains; the Fe polyhedra share edges with one another and form chains; no two Sn share an anion. All the bonds between cations and anions together form sheets.

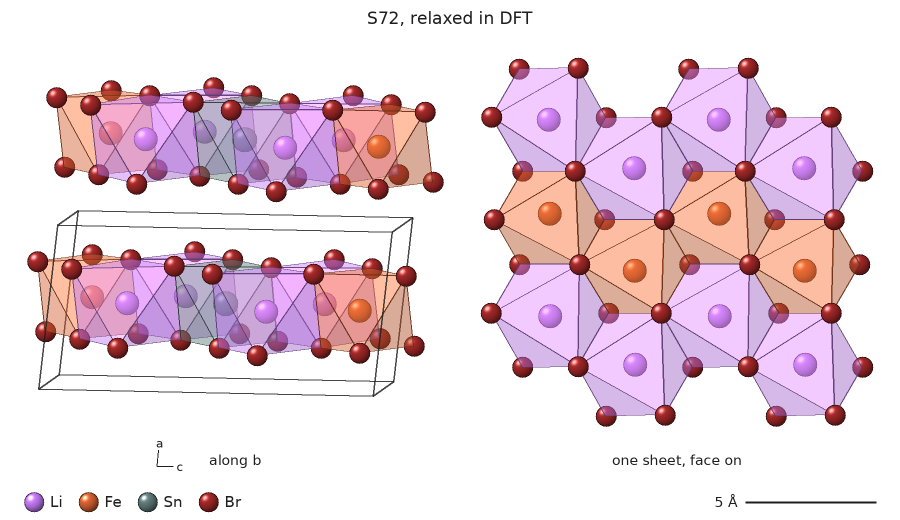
S72, relaxed in DFT, seen along b (left) and as one sheet, face on (right), with its conventional cell outlined. Polyhedra are drawn round Li, Fe and Sn.

Volume 26.27 Å³/atom. Energy +5.5 meV/atom above DFT's lowest, where the learned potential had +5.1 above its own lowest of these.
On the final k-mesh, 4×4×2, the largest force is 0.021 eV/Å.
The gap is 1.21 eV, and the smallest direct one 1.41 eV.
The valence top lies at Γ in the up spin, and is, by the weights at the k-mesh's own edge, 80% Br p and 19% Fe d. Its inverse masses along x, y and z are 0.15, -0.02 and 0.51 per electron mass.
The conduction bottom lies at Γ in the down spin, and is, by the weights at the k-mesh's own edge, 93% Fe d and 5% Br p. Its inverse masses along x, y and z are 0.00, 0.47 and 0.07 per electron mass.
The net moment's size is 10.00 μB for the 21 atoms, with Fe 3.89 and Br 0.00 to 0.20 in the atoms' spheres.
The relaxation and the bands in r²SCAN+rVV10 took 44.23 CPU core-hours.
The bands nearest the valence top, in eV from it, for the up spin:
Γ: -0.51 -0.48 -0.43 -0.42 -0.34 -0.30 -0.21 0.00 2.18 5.51 5.83 5.90 6.29 6.56 7.17 7.38
X: -0.55 -0.53 -0.47 -0.41 -0.29 -0.27 -0.18 -0.10 2.49 5.74 5.80 5.85 6.32 6.45 7.40 7.43
Y: -0.58 -0.44 -0.44 -0.42 -0.27 -0.18 -0.15 -0.11 2.36 5.81 5.97 6.04 6.10 6.34 7.31 7.37
Z: -0.56 -0.47 -0.44 -0.41 -0.36 -0.25 -0.18 -0.05 2.21 5.51 5.76 6.01 6.51 6.55 6.86 7.28
R: -0.77 -0.69 -0.62 -0.47 -0.45 -0.41 -0.23 -0.16 2.22 5.73 5.75 6.10 6.21 6.50 7.32 7.57
T: -0.51 -0.48 -0.45 -0.43 -0.28 -0.19 -0.16 -0.12 2.36 5.73 6.05 6.09 6.16 6.23 7.16 7.56
U: -0.62 -0.58 -0.52 -0.42 -0.31 -0.26 -0.23 -0.10 2.49 5.78 5.84 6.00 6.23 6.45 7.20 7.23
V: -0.71 -0.63 -0.58 -0.54 -0.45 -0.42 -0.26 -0.14 2.22 5.64 5.95 6.00 6.22 6.51 7.18 7.67
0.5 of the way from Γ to X: -0.54 -0.51 -0.44 -0.42 -0.38 -0.31 -0.15 -0.07 2.35 5.70 5.83 6.05 6.20 6.33 7.38 7.50
0.5 of the way from Y to Γ: -0.53 -0.47 -0.47 -0.39 -0.34 -0.27 -0.17 -0.03 2.29 5.75 5.88 6.08 6.15 6.38 7.15 7.29
0.5 of the way from Γ to Z: -0.54 -0.50 -0.47 -0.41 -0.35 -0.28 -0.19 -0.02 2.20 5.51 5.80 5.96 6.38 6.54 7.05 7.30
0.5 of the way from R to Γ: -0.67 -0.56 -0.51 -0.45 -0.43 -0.33 -0.17 -0.10 2.23 5.71 5.88 6.06 6.33 6.53 7.29 7.54
0.5 of the way from Γ to T: -0.52 -0.48 -0.44 -0.38 -0.34 -0.29 -0.16 -0.03 2.29 5.71 5.95 6.07 6.21 6.29 7.14 7.30
0.5 of the way from U to Γ: -0.53 -0.50 -0.49 -0.44 -0.39 -0.32 -0.15 -0.08 2.36 5.71 5.91 6.05 6.16 6.33 7.30 7.45
0.5 of the way from Γ to V: -0.62 -0.57 -0.49 -0.47 -0.41 -0.32 -0.17 -0.11 2.24 5.70 5.88 6.09 6.32 6.53 7.31 7.57
The bands nearest the valence top, in eV from it, for the down spin:
Γ: -0.71 -0.69 -0.56 -0.40 -0.38 -0.29 -0.21 -0.21 1.21 1.25 1.31 1.39 1.42 1.42 1.83 1.99
X: -0.69 -0.66 -0.58 -0.56 -0.50 -0.42 -0.40 -0.32 1.22 1.25 1.31 1.36 1.39 1.50 1.99 2.10
Y: -0.76 -0.62 -0.54 -0.48 -0.43 -0.40 -0.32 -0.30 1.24 1.25 1.33 1.34 1.41 1.42 1.96 2.05
Z: -0.83 -0.71 -0.49 -0.47 -0.40 -0.33 -0.23 -0.20 1.21 1.24 1.31 1.40 1.40 1.42 1.82 2.01
R: -0.87 -0.75 -0.72 -0.70 -0.68 -0.57 -0.46 -0.35 1.23 1.24 1.34 1.34 1.41 1.42 1.87 1.91
T: -0.84 -0.55 -0.50 -0.42 -0.42 -0.41 -0.34 -0.32 1.24 1.25 1.33 1.35 1.41 1.42 1.94 2.06
U: -0.76 -0.69 -0.68 -0.54 -0.52 -0.46 -0.37 -0.35 1.23 1.25 1.29 1.36 1.38 1.52 1.97 2.09
V: -0.84 -0.81 -0.78 -0.66 -0.60 -0.53 -0.46 -0.38 1.23 1.24 1.33 1.35 1.40 1.43 1.87 1.91
0.5 of the way from Γ to X: -0.72 -0.67 -0.64 -0.56 -0.48 -0.38 -0.34 -0.26 1.21 1.28 1.29 1.39 1.41 1.45 1.90 2.01
0.5 of the way from Y to Γ: -0.78 -0.72 -0.58 -0.52 -0.45 -0.32 -0.27 -0.21 1.26 1.28 1.31 1.34 1.40 1.43 1.92 1.97
0.5 of the way from Γ to Z: -0.70 -0.62 -0.54 -0.45 -0.41 -0.32 -0.21 -0.21 1.21 1.25 1.31 1.39 1.41 1.42 1.83 2.00
0.5 of the way from R to Γ: -0.79 -0.71 -0.70 -0.61 -0.54 -0.46 -0.39 -0.27 1.23 1.27 1.33 1.35 1.41 1.45 1.83 1.96
0.5 of the way from Γ to T: -0.74 -0.71 -0.62 -0.54 -0.44 -0.30 -0.27 -0.21 1.26 1.28 1.31 1.34 1.40 1.43 1.92 1.96
0.5 of the way from U to Γ: -0.72 -0.67 -0.58 -0.57 -0.51 -0.41 -0.35 -0.26 1.21 1.27 1.29 1.38 1.41 1.47 1.90 2.02
0.5 of the way from Γ to V: -0.80 -0.74 -0.70 -0.60 -0.51 -0.45 -0.40 -0.27 1.23 1.27 1.33 1.35 1.41 1.44 1.83 1.97
The density of states per eV and atom, smeared by 0.1 eV, against the energy in eV from the valence top. An orbital's share counts only what lies in the atoms' spheres. Energies with no states are left out. Columns: total, Fe d, Br p, Br d, Sn s, Sn p, up, down.
-7.0: 0.01 0.00 0.00 0.00 0.00 0.00 0.01 0.01
-6.8: 0.27 0.00 0.05 0.00 0.07 0.00 0.14 0.13
-6.6: 0.19 0.00 0.04 0.00 0.05 0.00 0.09 0.10
-5.2: 0.15 0.10 0.02 0.00 0.00 0.00 0.15 0.00
-5.0: 0.89 0.64 0.09 0.00 0.00 0.00 0.89 0.00
-4.8: 1.01 0.79 0.07 0.00 0.00 0.00 1.01 0.00
-4.6: 0.33 0.27 0.02 0.00 0.00 0.00 0.33 0.00
-4.4: 0.04 0.01 0.01 0.00 0.00 0.00 0.04 0.00
-4.2: 0.23 0.03 0.08 0.00 0.00 0.00 0.15 0.08
-4.0: 0.34 0.02 0.13 0.00 0.00 0.00 0.16 0.18
-3.8: 0.44 0.02 0.18 0.00 0.00 0.02 0.21 0.23
-3.6: 0.81 0.01 0.35 0.00 0.00 0.07 0.39 0.42
-3.4: 0.61 0.01 0.27 0.00 0.00 0.05 0.32 0.30
-3.2: 0.55 0.01 0.25 0.00 0.00 0.01 0.27 0.28
-3.0: 0.78 0.03 0.36 0.00 0.00 0.00 0.27 0.51
-2.8: 0.94 0.05 0.43 0.00 0.00 0.00 0.40 0.54
-2.6: 0.89 0.06 0.41 0.00 0.00 0.00 0.42 0.47
-2.4: 0.78 0.08 0.36 0.00 0.00 0.00 0.30 0.48
-2.2: 0.85 0.07 0.41 0.00 0.00 0.00 0.38 0.47
-2.0: 0.88 0.05 0.45 0.00 0.00 0.00 0.47 0.42
-1.8: 1.01 0.03 0.54 0.00 0.00 0.00 0.54 0.48
-1.6: 1.21 0.03 0.66 0.00 0.00 0.00 0.57 0.63
-1.4: 1.32 0.03 0.75 0.00 0.00 0.00 0.60 0.72
-1.2: 1.33 0.03 0.79 0.00 0.00 0.00 0.65 0.68
-1.0: 1.39 0.02 0.84 0.00 0.00 0.00 0.74 0.65
-0.8: 1.41 0.02 0.88 0.00 0.00 0.00 0.72 0.69
-0.6: 1.44 0.03 0.92 0.00 0.00 0.00 0.79 0.65
-0.4: 1.36 0.05 0.87 0.00 0.00 0.00 0.72 0.64
-0.2: 0.72 0.07 0.45 0.00 0.00 0.00 0.50 0.22
0.0: 0.17 0.02 0.10 0.00 0.00 0.00 0.17 0.01
1.0: 0.02 0.02 0.00 0.00 0.00 0.00 0.00 0.02
1.2: 0.51 0.40 0.03 0.00 0.00 0.00 0.00 0.51
1.4: 0.80 0.62 0.07 0.00 0.00 0.00 0.00 0.80
1.6: 0.10 0.08 0.01 0.00 0.00 0.00 0.00 0.10
1.8: 0.14 0.09 0.03 0.00 0.00 0.00 0.00 0.14
2.0: 0.41 0.25 0.09 0.00 0.00 0.00 0.01 0.40
2.2: 0.53 0.22 0.16 0.01 0.04 0.00 0.10 0.43
2.4: 0.31 0.04 0.12 0.01 0.05 0.00 0.12 0.19
2.6: 0.04 0.00 0.02 0.00 0.01 0.00 0.02 0.03
5.4: 0.01 0.00 0.00 0.00 0.00 0.00 0.01 0.00
5.6: 0.10 0.00 0.01 0.01 0.00 0.01 0.09 0.00
5.8: 0.35 0.00 0.05 0.02 0.00 0.05 0.27 0.08
6.0: 0.55 0.00 0.07 0.03 0.00 0.13 0.30 0.26
6.2: 0.58 0.00 0.08 0.04 0.00 0.16 0.31 0.27
6.4: 0.25 0.00 0.04 0.02 0.00 0.07 0.17 0.08
6.6: 0.16 0.00 0.02 0.01 0.00 0.03 0.05 0.11
6.8: 0.22 0.00 0.03 0.02 0.00 0.01 0.01 0.22
7.0: 0.13 0.00 0.02 0.01 0.00 0.00 0.02 0.11
7.2: 0.24 0.00 0.02 0.02 0.00 0.00 0.17 0.08
7.4: 0.43 0.00 0.03 0.03 0.00 0.01 0.24 0.19
7.6: 0.47 0.00 0.03 0.04 0.00 0.01 0.25 0.22
7.8: 0.61 0.00 0.04 0.05 0.00 0.01 0.34 0.27
8.0: 0.84 0.00 0.05 0.08 0.00 0.01 0.43 0.41
8.2: 0.85 0.00 0.05 0.09 0.00 0.01 0.41 0.44
8.4: 0.79 0.00 0.05 0.09 0.00 0.01 0.39 0.40
8.6: 0.82 0.01 0.06 0.09 0.00 0.01 0.44 0.39

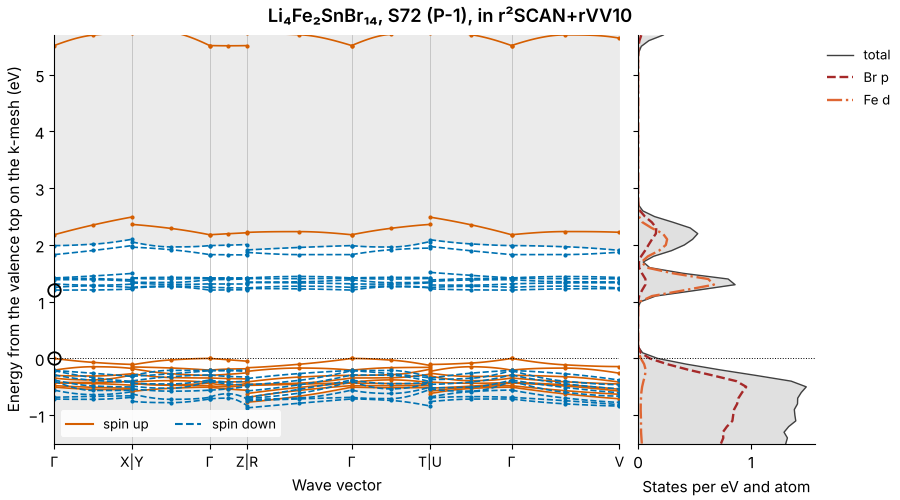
Bands and density of states of S72, in its cell of 21 atoms. The gap is 1.21 eV and between opposite spins. The valence top lies at Γ with most weight on Br p, and the conduction bottom at Γ with most on Fe d. Dots are calculated levels and lines join them in order of energy; only 16 bands round the valence top were kept for each spin, and any others lie in the grey areas. Rings mark the band edges.

S90, an ordered state, has 21 atoms in the cell that was calculated.
Its relaxation, from the learned potential's structure, with the volume in Å³/atom, the pressure in GPa, the largest force in eV/Å and the energy in meV/atom above the last step's:
26.603 +0.65 0.277 +1.49
27.138 +0.30 0.277 +1.11
27.042 +0.05 0.013 0.00
Relaxed:
P-1; a 6.665, b 6.719, c 13.300, α 99.4, β 99.5, γ 99.6
Li 2i 0.723 0.869 0.207
Li 2i 0.870 0.432 0.359
Fe 2i 0.740 0.747 0.875
Sn 1b 0.000 0.000 0.500
Br 2i 0.068 0.772 0.824
Br 2i 0.645 0.066 0.888
Br 2i 0.782 0.642 0.034
Br 2i 0.068 0.793 0.328
Br 2i 0.212 0.343 0.468
Br 2i 0.337 0.924 0.607
Br 2i 0.501 0.506 0.252
Li has 6 Br at 2.67–2.84 Å; Fe has 4 Br at 2.32–2.38 Å; Sn has 6 Br at 2.62–2.63 Å.
By those neighbours, the Li polyhedra share edges with one another and form chains; no two Fe share an anion; no two Sn share an anion. All the bonds between cations and anions together form a three-dimensional network.

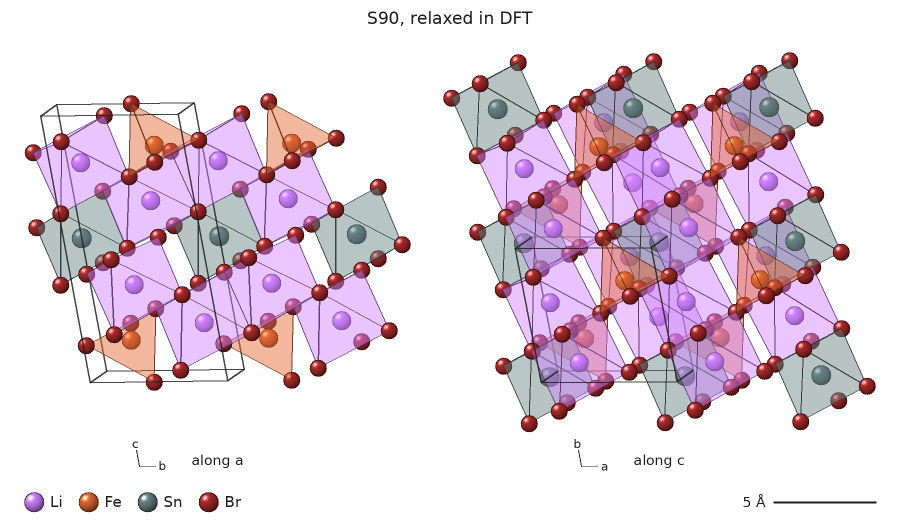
S90, relaxed in DFT, seen along a (left) and along c (right), with its conventional cell outlined. Polyhedra are drawn round Li, Fe and Sn.

Volume 27.04 Å³/atom. Energy +0.6 meV/atom above DFT's lowest, where the learned potential had +7.2 above its own lowest of these.
On the final k-mesh, 4×4×2, the largest force is 0.021 eV/Å.
The gap is 1.57 eV, and the smallest direct one 1.91 eV.
The valence top lies at Γ in the up spin, and is, by the weights at the k-mesh's own edge, 86% Br p and 14% Fe d. Its inverse masses along x, y and z are 1.48, 0.50 and 0.06 per electron mass.
The conduction bottom lies at Z in the down spin, and is, by the weights at the k-mesh's own edge, 92% Fe d and 7% Br p. Its inverse masses along x, y and z are 0.36, 0.06 and 0.07 per electron mass.
The net moment's size is 10.00 μB for the 21 atoms, with Fe 3.81 and Br 0.01 to 0.20 in the atoms' spheres.
The relaxation and the bands in r²SCAN+rVV10 took 22.97 CPU core-hours.
The bands nearest the valence top, in eV from it, for the up spin:
Γ: -0.67 -0.57 -0.53 -0.39 -0.31 -0.13 -0.03 0.00 2.16 5.45 5.62 6.14 6.21 6.68 7.21 7.49
X: -0.65 -0.63 -0.61 -0.42 -0.38 -0.34 -0.06 0.00 2.20 5.54 5.75 6.19 6.20 6.37 7.13 7.22
Y: -0.60 -0.60 -0.56 -0.47 -0.34 -0.32 -0.21 -0.21 2.22 5.71 5.89 6.12 6.49 6.60 6.65 7.32
Z: -0.72 -0.68 -0.49 -0.41 -0.38 -0.35 -0.23 -0.15 2.24 5.79 5.84 6.20 6.38 6.51 6.62 7.37
R_2: -0.78 -0.77 -0.72 -0.60 -0.45 -0.45 -0.32 -0.25 2.07 5.82 5.99 6.25 6.56 6.76 6.80 7.24
T_2: -0.83 -0.81 -0.77 -0.53 -0.43 -0.37 -0.29 -0.28 2.07 5.82 5.92 6.27 6.57 6.62 6.66 7.41
U_2: -0.73 -0.65 -0.62 -0.41 -0.30 -0.27 -0.27 -0.16 2.25 5.66 5.89 6.14 6.42 6.53 6.91 7.16
V_2: -0.65 -0.60 -0.48 -0.47 -0.34 -0.29 -0.21 -0.20 2.23 5.74 5.94 6.12 6.36 6.55 6.84 7.21
0.1 of the way from Γ to X: -0.67 -0.57 -0.53 -0.40 -0.31 -0.13 -0.03 0.00 2.16 5.46 5.62 6.14 6.21 6.67 7.20 7.49
0.2 of the way from Γ to X: -0.67 -0.58 -0.54 -0.40 -0.31 -0.15 -0.03 0.00 2.17 5.46 5.63 6.15 6.21 6.65 7.19 7.47
0.3 of the way from Γ to X: -0.67 -0.59 -0.54 -0.40 -0.32 -0.17 -0.04 0.00 2.17 5.47 5.64 6.15 6.21 6.61 7.17 7.44
0.4 of the way from Γ to X: -0.67 -0.60 -0.55 -0.39 -0.32 -0.20 -0.04 0.00 2.17 5.48 5.66 6.16 6.21 6.56 7.15 7.41
0.5 of the way from Γ to X: -0.67 -0.61 -0.56 -0.39 -0.33 -0.24 -0.04 0.00 2.18 5.49 5.68 6.17 6.21 6.51 7.13 7.38
0.6 of the way from Γ to X: -0.68 -0.63 -0.57 -0.39 -0.33 -0.29 -0.05 0.00 2.19 5.51 5.70 6.18 6.21 6.47 7.11 7.34
0.7 of the way from Γ to X: -0.68 -0.64 -0.58 -0.39 -0.34 -0.33 -0.05 0.00 2.19 5.52 5.72 6.18 6.20 6.43 7.11 7.30
0.8 of the way from Γ to X: -0.67 -0.64 -0.60 -0.39 -0.37 -0.34 -0.05 0.00 2.20 5.53 5.73 6.19 6.20 6.39 7.11 7.27
0.9 of the way from Γ to X: -0.66 -0.64 -0.61 -0.41 -0.38 -0.34 -0.05 0.00 2.20 5.54 5.74 6.19 6.20 6.38 7.12 7.23
0.1 of the way from Y to Γ: -0.60 -0.58 -0.56 -0.46 -0.37 -0.30 -0.25 -0.17 2.22 5.71 5.89 6.11 6.48 6.57 6.66 7.32
0.2 of the way from Y to Γ: -0.61 -0.57 -0.54 -0.43 -0.40 -0.30 -0.26 -0.14 2.22 5.72 5.89 6.09 6.45 6.51 6.71 7.30
0.3 of the way from Y to Γ: -0.61 -0.57 -0.53 -0.43 -0.41 -0.32 -0.23 -0.11 2.22 5.74 5.88 6.04 6.37 6.49 6.78 7.28
0.4 of the way from Y to Γ: -0.57 -0.56 -0.55 -0.46 -0.40 -0.31 -0.20 -0.09 2.21 5.74 5.88 5.99 6.29 6.50 6.86 7.27
0.5 of the way from Y to Γ: -0.59 -0.56 -0.53 -0.47 -0.39 -0.28 -0.17 -0.07 2.21 5.71 5.86 5.94 6.24 6.54 6.94 7.28
0.6 of the way from Y to Γ: -0.63 -0.59 -0.52 -0.45 -0.36 -0.24 -0.14 -0.05 2.20 5.65 5.79 5.96 6.21 6.57 7.04 7.31
0.7 of the way from Y to Γ: -0.65 -0.61 -0.52 -0.43 -0.34 -0.20 -0.10 -0.03 2.19 5.58 5.73 6.01 6.20 6.61 7.14 7.35
0.8 of the way from Y to Γ: -0.65 -0.60 -0.52 -0.41 -0.32 -0.16 -0.07 -0.01 2.17 5.51 5.67 6.08 6.20 6.64 7.25 7.32
0.9 of the way from Y to Γ: -0.66 -0.58 -0.53 -0.40 -0.31 -0.14 -0.04 0.00 2.16 5.47 5.63 6.13 6.20 6.67 7.24 7.38
0.1 of the way from Γ to Z: -0.66 -0.59 -0.53 -0.39 -0.31 -0.13 -0.04 -0.01 2.16 5.46 5.64 6.15 6.20 6.67 7.23 7.40
0.2 of the way from Γ to Z: -0.65 -0.62 -0.53 -0.39 -0.32 -0.15 -0.07 -0.03 2.17 5.48 5.69 6.16 6.17 6.63 7.26 7.30
0.3 of the way from Γ to Z: -0.70 -0.60 -0.54 -0.39 -0.35 -0.18 -0.11 -0.04 2.19 5.52 5.77 6.13 6.18 6.59 7.14 7.30
0.4 of the way from Γ to Z: -0.69 -0.58 -0.55 -0.42 -0.37 -0.22 -0.15 -0.05 2.20 5.57 5.86 6.08 6.19 6.57 7.02 7.26
0.5 of the way from Γ to Z: -0.65 -0.58 -0.57 -0.46 -0.37 -0.27 -0.19 -0.07 2.21 5.63 5.96 6.03 6.21 6.56 6.91 7.21
0.6 of the way from Γ to Z: -0.67 -0.62 -0.55 -0.46 -0.35 -0.30 -0.23 -0.08 2.23 5.69 5.97 6.05 6.22 6.55 6.82 7.19
0.7 of the way from Γ to Z: -0.70 -0.63 -0.52 -0.43 -0.36 -0.32 -0.26 -0.10 2.23 5.75 5.91 6.12 6.25 6.55 6.74 7.21
0.8 of the way from Γ to Z: -0.70 -0.64 -0.50 -0.41 -0.37 -0.34 -0.26 -0.12 2.24 5.79 5.86 6.17 6.30 6.54 6.68 7.27
0.9 of the way from Γ to Z: -0.71 -0.67 -0.49 -0.41 -0.38 -0.35 -0.24 -0.14 2.24 5.80 5.84 6.19 6.35 6.52 6.64 7.34
0.1 of the way from R_2 to Γ: -0.79 -0.76 -0.73 -0.61 -0.45 -0.42 -0.33 -0.24 2.08 5.84 5.98 6.25 6.57 6.75 6.81 7.25
0.2 of the way from R_2 to Γ: -0.79 -0.75 -0.72 -0.62 -0.44 -0.39 -0.33 -0.22 2.09 5.89 5.95 6.23 6.60 6.71 6.84 7.28
0.3 of the way from R_2 to Γ: -0.74 -0.72 -0.67 -0.65 -0.45 -0.39 -0.30 -0.20 2.11 5.89 5.96 6.19 6.62 6.64 6.89 7.29
0.4 of the way from R_2 to Γ: -0.71 -0.69 -0.66 -0.60 -0.47 -0.39 -0.24 -0.17 2.13 5.82 6.02 6.15 6.51 6.65 6.98 7.32
0.5 of the way from R_2 to Γ: -0.69 -0.66 -0.64 -0.55 -0.48 -0.36 -0.18 -0.15 2.16 5.73 6.06 6.09 6.37 6.65 7.08 7.36
0.6 of the way from R_2 to Γ: -0.68 -0.66 -0.60 -0.51 -0.45 -0.29 -0.14 -0.12 2.17 5.64 6.00 6.09 6.26 6.63 7.18 7.38
0.7 of the way from R_2 to Γ: -0.68 -0.65 -0.58 -0.45 -0.42 -0.21 -0.12 -0.08 2.18 5.56 5.87 6.10 6.23 6.62 7.26 7.40
0.8 of the way from R_2 to Γ: -0.70 -0.65 -0.56 -0.41 -0.36 -0.16 -0.08 -0.04 2.17 5.50 5.74 6.11 6.22 6.64 7.31 7.42
0.9 of the way from R_2 to Γ: -0.67 -0.61 -0.53 -0.40 -0.31 -0.14 -0.04 -0.01 2.17 5.46 5.65 6.13 6.21 6.67 7.25 7.46
0.1 of the way from Γ to T_2: -0.68 -0.60 -0.53 -0.40 -0.31 -0.13 -0.04 -0.02 2.16 5.46 5.65 6.14 6.21 6.67 7.24 7.46
0.2 of the way from Γ to T_2: -0.70 -0.65 -0.55 -0.42 -0.34 -0.15 -0.09 -0.04 2.17 5.50 5.73 6.13 6.22 6.64 7.28 7.44
0.3 of the way from Γ to T_2: -0.71 -0.66 -0.59 -0.44 -0.41 -0.21 -0.12 -0.07 2.17 5.56 5.83 6.12 6.25 6.62 7.26 7.44
0.4 of the way from Γ to T_2: -0.69 -0.69 -0.65 -0.49 -0.44 -0.30 -0.14 -0.11 2.17 5.65 5.93 6.10 6.30 6.62 7.18 7.39
0.5 of the way from Γ to T_2: -0.72 -0.70 -0.68 -0.54 -0.44 -0.36 -0.18 -0.15 2.15 5.73 6.03 6.07 6.38 6.63 7.08 7.33
0.6 of the way from Γ to T_2: -0.75 -0.73 -0.68 -0.59 -0.45 -0.38 -0.23 -0.18 2.13 5.80 6.03 6.11 6.45 6.64 6.97 7.33
0.7 of the way from Γ to T_2: -0.78 -0.75 -0.69 -0.62 -0.42 -0.38 -0.29 -0.21 2.11 5.85 5.96 6.17 6.51 6.63 6.85 7.34
0.8 of the way from Γ to T_2: -0.79 -0.76 -0.72 -0.58 -0.41 -0.35 -0.34 -0.23 2.09 5.89 5.90 6.22 6.56 6.61 6.75 7.38
0.9 of the way from Γ to T_2: -0.80 -0.80 -0.75 -0.54 -0.42 -0.37 -0.31 -0.26 2.07 5.84 5.91 6.25 6.57 6.62 6.68 7.41
0.1 of the way from U_2 to Γ: -0.72 -0.63 -0.62 -0.41 -0.31 -0.27 -0.26 -0.16 2.25 5.66 5.89 6.14 6.38 6.57 6.91 7.16
0.2 of the way from U_2 to Γ: -0.72 -0.62 -0.60 -0.40 -0.32 -0.28 -0.23 -0.14 2.24 5.64 5.91 6.14 6.31 6.62 6.91 7.17
0.3 of the way from U_2 to Γ: -0.72 -0.61 -0.58 -0.41 -0.33 -0.27 -0.21 -0.13 2.24 5.62 5.94 6.14 6.22 6.67 6.93 7.17
0.4 of the way from U_2 to Γ: -0.72 -0.61 -0.56 -0.42 -0.34 -0.24 -0.19 -0.11 2.23 5.59 5.98 6.12 6.15 6.69 6.97 7.17
0.5 of the way from U_2 to Γ: -0.69 -0.62 -0.56 -0.43 -0.36 -0.20 -0.17 -0.08 2.22 5.55 5.97 6.07 6.15 6.67 7.06 7.19
0.6 of the way from U_2 to Γ: -0.69 -0.57 -0.56 -0.42 -0.37 -0.17 -0.15 -0.06 2.21 5.52 5.88 6.09 6.15 6.66 7.15 7.22
0.7 of the way from U_2 to Γ: -0.72 -0.59 -0.53 -0.38 -0.37 -0.15 -0.12 -0.04 2.19 5.49 5.78 6.14 6.15 6.65 7.21 7.28
0.8 of the way from U_2 to Γ: -0.66 -0.63 -0.53 -0.39 -0.33 -0.14 -0.07 -0.03 2.18 5.47 5.70 6.15 6.17 6.66 7.22 7.35
0.9 of the way from U_2 to Γ: -0.66 -0.59 -0.53 -0.39 -0.31 -0.13 -0.04 -0.01 2.17 5.46 5.64 6.14 6.20 6.68 7.21 7.43
0.1 of the way from Γ to V_2: -0.67 -0.57 -0.53 -0.40 -0.31 -0.13 -0.05 0.00 2.17 5.47 5.63 6.13 6.20 6.67 7.20 7.39
0.2 of the way from Γ to V_2: -0.64 -0.59 -0.53 -0.42 -0.32 -0.15 -0.09 -0.01 2.18 5.52 5.67 6.10 6.19 6.65 7.18 7.30
0.3 of the way from Γ to V_2: -0.61 -0.59 -0.54 -0.44 -0.33 -0.17 -0.16 -0.03 2.19 5.59 5.72 6.06 6.17 6.62 7.13 7.26
0.4 of the way from Γ to V_2: -0.63 -0.55 -0.53 -0.43 -0.35 -0.24 -0.20 -0.05 2.20 5.68 5.78 6.02 6.15 6.58 7.05 7.27
0.5 of the way from Γ to V_2: -0.61 -0.55 -0.50 -0.41 -0.37 -0.29 -0.23 -0.07 2.21 5.78 5.81 6.02 6.14 6.55 6.98 7.30
0.6 of the way from Γ to V_2: -0.59 -0.55 -0.48 -0.42 -0.38 -0.31 -0.26 -0.09 2.22 5.80 5.86 6.07 6.15 6.53 6.92 7.31
0.7 of the way from Γ to V_2: -0.62 -0.54 -0.47 -0.44 -0.38 -0.30 -0.27 -0.12 2.23 5.77 5.91 6.10 6.21 6.51 6.88 7.27
0.8 of the way from Γ to V_2: -0.65 -0.55 -0.47 -0.44 -0.38 -0.28 -0.26 -0.15 2.23 5.75 5.93 6.11 6.29 6.52 6.86 7.23
0.9 of the way from Γ to V_2: -0.66 -0.58 -0.48 -0.46 -0.35 -0.29 -0.23 -0.18 2.23 5.74 5.94 6.12 6.34 6.54 6.84 7.22
The bands nearest the valence top, in eV from it, for the down spin:
Γ: -0.83 -0.82 -0.76 -0.71 -0.64 -0.54 -0.48 -0.39 1.67 1.71 1.72 1.76 1.98 2.02 2.04 2.07
X: -0.84 -0.78 -0.75 -0.71 -0.59 -0.58 -0.48 -0.43 1.67 1.72 1.72 1.76 1.98 1.98 2.02 2.04
Y: -0.86 -0.79 -0.74 -0.65 -0.61 -0.48 -0.41 -0.34 1.61 1.71 1.72 1.78 1.94 1.97 1.99 2.03
Z: -0.78 -0.74 -0.71 -0.68 -0.61 -0.60 -0.54 -0.41 1.57 1.68 1.72 1.74 1.95 1.95 2.05 2.08
R_2: -0.92 -0.80 -0.68 -0.67 -0.62 -0.62 -0.54 -0.46 1.59 1.66 1.68 1.71 1.90 1.91 1.97 2.01
T_2: -0.86 -0.78 -0.78 -0.65 -0.63 -0.57 -0.56 -0.40 1.58 1.66 1.69 1.71 1.85 1.92 2.00 2.02
U_2: -0.84 -0.80 -0.71 -0.70 -0.62 -0.57 -0.55 -0.43 1.57 1.67 1.70 1.75 1.95 1.96 2.05 2.08
V_2: -0.94 -0.74 -0.70 -0.68 -0.61 -0.50 -0.41 -0.30 1.60 1.72 1.72 1.79 1.94 1.96 1.98 2.03
0.1 of the way from Γ to X: -0.83 -0.82 -0.76 -0.71 -0.64 -0.54 -0.48 -0.39 1.67 1.71 1.72 1.76 1.98 2.02 2.04 2.07
0.2 of the way from Γ to X: -0.82 -0.82 -0.77 -0.71 -0.64 -0.54 -0.48 -0.40 1.67 1.71 1.72 1.76 1.98 2.02 2.04 2.07
0.3 of the way from Γ to X: -0.82 -0.81 -0.78 -0.71 -0.63 -0.55 -0.48 -0.40 1.67 1.71 1.72 1.76 1.98 2.02 2.04 2.07
0.4 of the way from Γ to X: -0.81 -0.80 -0.79 -0.71 -0.63 -0.55 -0.48 -0.40 1.67 1.71 1.72 1.76 1.98 2.02 2.04 2.06
0.5 of the way from Γ to X: -0.80 -0.80 -0.79 -0.71 -0.62 -0.56 -0.48 -0.41 1.67 1.71 1.72 1.76 1.98 2.01 2.04 2.05
0.6 of the way from Γ to X: -0.81 -0.79 -0.78 -0.71 -0.62 -0.56 -0.48 -0.41 1.67 1.71 1.72 1.76 1.98 2.01 2.03 2.04
0.7 of the way from Γ to X: -0.82 -0.79 -0.77 -0.71 -0.61 -0.57 -0.48 -0.42 1.67 1.72 1.72 1.76 1.98 2.00 2.03 2.04
0.8 of the way from Γ to X: -0.83 -0.79 -0.76 -0.71 -0.60 -0.57 -0.48 -0.42 1.67 1.72 1.72 1.76 1.98 1.99 2.02 2.04
0.9 of the way from Γ to X: -0.84 -0.78 -0.75 -0.71 -0.60 -0.58 -0.48 -0.42 1.67 1.72 1.72 1.76 1.98 1.99 2.02 2.04
0.1 of the way from Y to Γ: -0.86 -0.79 -0.74 -0.64 -0.61 -0.48 -0.41 -0.34 1.61 1.71 1.72 1.78 1.94 1.97 1.99 2.03
0.2 of the way from Y to Γ: -0.87 -0.78 -0.74 -0.64 -0.62 -0.49 -0.43 -0.34 1.61 1.71 1.72 1.78 1.94 1.98 2.00 2.04
0.3 of the way from Y to Γ: -0.85 -0.78 -0.73 -0.64 -0.63 -0.50 -0.46 -0.34 1.61 1.71 1.73 1.78 1.94 1.98 2.01 2.05
0.4 of the way from Y to Γ: -0.83 -0.79 -0.71 -0.65 -0.64 -0.52 -0.47 -0.35 1.62 1.71 1.73 1.77 1.95 1.99 2.02 2.06
0.5 of the way from Y to Γ: -0.84 -0.79 -0.71 -0.67 -0.65 -0.55 -0.48 -0.35 1.63 1.71 1.74 1.76 1.96 2.00 2.02 2.07
0.6 of the way from Y to Γ: -0.84 -0.80 -0.74 -0.67 -0.66 -0.56 -0.48 -0.36 1.64 1.71 1.74 1.76 1.96 2.01 2.02 2.07
0.7 of the way from Y to Γ: -0.83 -0.82 -0.77 -0.67 -0.66 -0.56 -0.48 -0.37 1.65 1.71 1.73 1.76 1.97 2.02 2.02 2.07
0.8 of the way from Y to Γ: -0.83 -0.83 -0.76 -0.69 -0.66 -0.55 -0.48 -0.38 1.66 1.71 1.73 1.76 1.98 2.02 2.03 2.07
0.9 of the way from Y to Γ: -0.83 -0.83 -0.76 -0.71 -0.65 -0.55 -0.48 -0.39 1.67 1.71 1.72 1.76 1.98 2.02 2.04 2.07
0.1 of the way from Γ to Z: -0.84 -0.82 -0.75 -0.72 -0.64 -0.55 -0.48 -0.39 1.67 1.71 1.72 1.75 1.98 2.02 2.04 2.07
0.2 of the way from Γ to Z: -0.86 -0.82 -0.73 -0.73 -0.64 -0.56 -0.48 -0.40 1.66 1.72 1.72 1.75 1.97 2.02 2.03 2.07
0.3 of the way from Γ to Z: -0.86 -0.81 -0.75 -0.72 -0.64 -0.56 -0.48 -0.41 1.65 1.71 1.73 1.75 1.96 2.01 2.02 2.07
0.4 of the way from Γ to Z: -0.86 -0.81 -0.75 -0.70 -0.64 -0.57 -0.49 -0.42 1.64 1.70 1.74 1.74 1.95 1.99 2.02 2.07
0.5 of the way from Γ to Z: -0.85 -0.80 -0.73 -0.69 -0.63 -0.57 -0.50 -0.43 1.62 1.70 1.73 1.75 1.94 1.98 2.03 2.08
0.6 of the way from Γ to Z: -0.83 -0.79 -0.72 -0.68 -0.61 -0.57 -0.52 -0.43 1.61 1.70 1.72 1.76 1.94 1.97 2.03 2.08
0.7 of the way from Γ to Z: -0.81 -0.78 -0.71 -0.67 -0.60 -0.57 -0.54 -0.43 1.59 1.69 1.71 1.76 1.94 1.96 2.04 2.09
0.8 of the way from Γ to Z: -0.78 -0.78 -0.72 -0.67 -0.60 -0.57 -0.55 -0.42 1.58 1.69 1.71 1.75 1.94 1.96 2.04 2.09
0.9 of the way from Γ to Z: -0.78 -0.75 -0.72 -0.67 -0.61 -0.59 -0.54 -0.41 1.57 1.68 1.72 1.74 1.95 1.95 2.05 2.08
0.1 of the way from R_2 to Γ: -0.92 -0.81 -0.73 -0.66 -0.61 -0.60 -0.55 -0.46 1.59 1.66 1.69 1.71 1.90 1.92 1.98 2.01
0.2 of the way from R_2 to Γ: -0.90 -0.82 -0.76 -0.67 -0.61 -0.57 -0.54 -0.47 1.60 1.66 1.70 1.71 1.90 1.93 1.98 2.02
0.3 of the way from R_2 to Γ: -0.89 -0.82 -0.77 -0.69 -0.62 -0.54 -0.53 -0.48 1.60 1.66 1.71 1.72 1.91 1.95 1.99 2.03
0.4 of the way from R_2 to Γ: -0.90 -0.81 -0.73 -0.70 -0.64 -0.53 -0.52 -0.48 1.62 1.67 1.72 1.73 1.92 1.97 2.01 2.04
0.5 of the way from R_2 to Γ: -0.87 -0.83 -0.72 -0.69 -0.67 -0.54 -0.52 -0.45 1.64 1.67 1.73 1.74 1.93 1.99 2.02 2.04
0.6 of the way from R_2 to Γ: -0.85 -0.84 -0.73 -0.70 -0.64 -0.57 -0.51 -0.43 1.66 1.67 1.74 1.74 1.95 1.99 2.02 2.05
0.7 of the way from R_2 to Γ: -0.87 -0.82 -0.74 -0.70 -0.63 -0.59 -0.49 -0.41 1.67 1.68 1.73 1.75 1.96 2.00 2.03 2.06
0.8 of the way from R_2 to Γ: -0.84 -0.83 -0.74 -0.68 -0.65 -0.59 -0.48 -0.40 1.67 1.70 1.73 1.75 1.97 2.02 2.02 2.07
0.9 of the way from R_2 to Γ: -0.84 -0.83 -0.75 -0.70 -0.64 -0.56 -0.48 -0.39 1.67 1.71 1.72 1.75 1.98 2.02 2.04 2.07
0.1 of the way from Γ to T_2: -0.85 -0.82 -0.74 -0.71 -0.64 -0.55 -0.48 -0.39 1.67 1.71 1.72 1.75 1.98 2.02 2.04 2.07
0.2 of the way from Γ to T_2: -0.86 -0.82 -0.74 -0.68 -0.66 -0.58 -0.48 -0.40 1.67 1.70 1.72 1.75 1.97 2.02 2.03 2.07
0.3 of the way from Γ to T_2: -0.87 -0.80 -0.76 -0.68 -0.65 -0.58 -0.48 -0.41 1.67 1.67 1.73 1.75 1.95 2.01 2.02 2.06
0.4 of the way from Γ to T_2: -0.85 -0.79 -0.77 -0.69 -0.67 -0.56 -0.49 -0.43 1.65 1.67 1.73 1.75 1.93 2.00 2.02 2.04
0.5 of the way from Γ to T_2: -0.85 -0.78 -0.74 -0.70 -0.68 -0.54 -0.51 -0.45 1.63 1.67 1.73 1.75 1.92 1.98 2.02 2.03
0.6 of the way from Γ to T_2: -0.87 -0.78 -0.74 -0.69 -0.67 -0.54 -0.52 -0.46 1.61 1.67 1.72 1.74 1.90 1.97 2.01 2.04
0.7 of the way from Γ to T_2: -0.88 -0.80 -0.73 -0.67 -0.65 -0.56 -0.53 -0.45 1.60 1.66 1.71 1.73 1.88 1.95 2.00 2.04
0.8 of the way from Γ to T_2: -0.87 -0.81 -0.73 -0.66 -0.62 -0.59 -0.54 -0.43 1.59 1.66 1.70 1.72 1.86 1.93 2.00 2.03
0.9 of the way from Γ to T_2: -0.86 -0.80 -0.76 -0.65 -0.62 -0.58 -0.55 -0.41 1.58 1.66 1.69 1.71 1.85 1.92 2.00 2.02
0.1 of the way from U_2 to Γ: -0.85 -0.80 -0.72 -0.70 -0.62 -0.56 -0.55 -0.43 1.58 1.68 1.70 1.75 1.95 1.96 2.05 2.08
0.2 of the way from U_2 to Γ: -0.86 -0.80 -0.73 -0.71 -0.63 -0.55 -0.54 -0.43 1.59 1.68 1.70 1.75 1.95 1.96 2.05 2.08
0.3 of the way from U_2 to Γ: -0.85 -0.80 -0.74 -0.71 -0.64 -0.54 -0.52 -0.43 1.60 1.70 1.70 1.75 1.95 1.96 2.05 2.09
0.4 of the way from U_2 to Γ: -0.85 -0.80 -0.75 -0.71 -0.65 -0.55 -0.50 -0.42 1.61 1.70 1.71 1.75 1.95 1.96 2.04 2.08
0.5 of the way from U_2 to Γ: -0.83 -0.80 -0.77 -0.71 -0.66 -0.56 -0.49 -0.41 1.63 1.70 1.72 1.75 1.96 1.97 2.04 2.08
0.6 of the way from U_2 to Γ: -0.82 -0.81 -0.78 -0.71 -0.66 -0.57 -0.48 -0.40 1.64 1.70 1.73 1.74 1.96 1.98 2.03 2.08
0.7 of the way from U_2 to Γ: -0.83 -0.82 -0.77 -0.71 -0.64 -0.58 -0.48 -0.39 1.65 1.71 1.73 1.75 1.97 2.00 2.03 2.07
0.8 of the way from U_2 to Γ: -0.85 -0.82 -0.75 -0.71 -0.63 -0.57 -0.48 -0.39 1.66 1.71 1.72 1.75 1.98 2.02 2.02 2.07
0.9 of the way from U_2 to Γ: -0.84 -0.82 -0.76 -0.71 -0.63 -0.55 -0.48 -0.39 1.67 1.71 1.72 1.75 1.98 2.02 2.04 2.07
0.1 of the way from Γ to V_2: -0.83 -0.82 -0.75 -0.71 -0.64 -0.54 -0.48 -0.39 1.67 1.71 1.72 1.75 1.98 2.02 2.04 2.07
0.2 of the way from Γ to V_2: -0.82 -0.82 -0.75 -0.71 -0.65 -0.55 -0.49 -0.38 1.66 1.72 1.72 1.75 1.97 2.02 2.03 2.07
0.3 of the way from Γ to V_2: -0.83 -0.79 -0.76 -0.70 -0.64 -0.57 -0.49 -0.36 1.65 1.71 1.73 1.75 1.97 2.02 2.03 2.07
0.4 of the way from Γ to V_2: -0.84 -0.79 -0.75 -0.70 -0.62 -0.58 -0.48 -0.34 1.64 1.71 1.74 1.75 1.96 2.00 2.03 2.07
0.5 of the way from Γ to V_2: -0.84 -0.80 -0.73 -0.69 -0.60 -0.57 -0.47 -0.33 1.63 1.71 1.74 1.76 1.95 1.99 2.02 2.07
0.6 of the way from Γ to V_2: -0.85 -0.79 -0.73 -0.68 -0.61 -0.55 -0.46 -0.32 1.62 1.71 1.73 1.77 1.94 1.98 2.01 2.07
0.7 of the way from Γ to V_2: -0.87 -0.77 -0.73 -0.66 -0.61 -0.53 -0.44 -0.31 1.61 1.71 1.73 1.78 1.93 1.97 2.00 2.05
0.8 of the way from Γ to V_2: -0.90 -0.75 -0.73 -0.65 -0.62 -0.51 -0.42 -0.31 1.61 1.72 1.73 1.79 1.93 1.96 1.99 2.04
0.9 of the way from Γ to V_2: -0.92 -0.74 -0.71 -0.66 -0.62 -0.50 -0.41 -0.30 1.60 1.72 1.72 1.79 1.94 1.96 1.98 2.03
The density of states per eV and atom, smeared by 0.1 eV, against the energy in eV from the valence top. An orbital's share counts only what lies in the atoms' spheres. Energies with no states are left out. Columns: total, Fe d, Br p, Br d, Sn s, Sn p, up, down.
-7.0: 0.09 0.00 0.02 0.00 0.02 0.00 0.05 0.04
-6.8: 0.36 0.00 0.07 0.00 0.10 0.00 0.18 0.18
-6.6: 0.03 0.00 0.01 0.00 0.01 0.00 0.02 0.02
-5.0: 0.01 0.01 0.00 0.00 0.00 0.00 0.01 0.00
-4.8: 0.54 0.37 0.08 0.00 0.00 0.00 0.54 0.00
-4.6: 1.02 0.73 0.13 0.00 0.00 0.00 1.02 0.00
-4.4: 0.74 0.58 0.05 0.00 0.00 0.00 0.74 0.00
-4.2: 0.15 0.06 0.04 0.00 0.00 0.00 0.14 0.00
-4.0: 0.40 0.01 0.17 0.00 0.00 0.00 0.36 0.04
-3.8: 0.61 0.01 0.26 0.00 0.00 0.04 0.18 0.43
-3.6: 0.97 0.01 0.42 0.00 0.00 0.08 0.42 0.55
-3.4: 0.31 0.00 0.14 0.00 0.00 0.03 0.14 0.17
-3.2: 0.19 0.01 0.09 0.00 0.00 0.00 0.05 0.14
-3.0: 0.75 0.04 0.35 0.00 0.00 0.00 0.22 0.53
-2.8: 0.88 0.05 0.41 0.00 0.00 0.00 0.36 0.52
-2.6: 0.90 0.06 0.43 0.00 0.00 0.00 0.45 0.46
-2.4: 0.85 0.05 0.41 0.00 0.00 0.00 0.38 0.47
-2.2: 0.99 0.05 0.49 0.00 0.00 0.00 0.43 0.56
-2.0: 1.11 0.06 0.56 0.00 0.00 0.00 0.51 0.60
-1.8: 1.07 0.06 0.56 0.00 0.00 0.00 0.53 0.54
-1.6: 1.16 0.05 0.63 0.00 0.00 0.00 0.59 0.58
-1.4: 1.44 0.06 0.81 0.00 0.00 0.00 0.73 0.70
-1.2: 1.57 0.06 0.91 0.00 0.00 0.00 0.76 0.81
-1.0: 1.60 0.06 0.95 0.00 0.00 0.00 0.88 0.72
-0.8: 1.64 0.06 1.00 0.00 0.00 0.00 0.85 0.80
-0.6: 1.44 0.06 0.89 0.00 0.00 0.00 0.72 0.73
-0.4: 0.96 0.06 0.59 0.00 0.00 0.00 0.57 0.39
-0.2: 0.47 0.04 0.29 0.00 0.00 0.00 0.44 0.03
0.0: 0.11 0.01 0.07 0.00 0.00 0.00 0.11 0.00
1.4: 0.03 0.02 0.00 0.00 0.00 0.00 0.00 0.03
1.6: 0.47 0.36 0.05 0.00 0.00 0.00 0.00 0.47
1.8: 0.60 0.42 0.07 0.01 0.00 0.00 0.00 0.60
2.0: 0.96 0.58 0.17 0.01 0.02 0.00 0.04 0.92
2.2: 0.69 0.24 0.20 0.01 0.07 0.00 0.17 0.52
2.4: 0.10 0.01 0.04 0.00 0.02 0.00 0.03 0.07
5.4: 0.01 0.00 0.00 0.00 0.00 0.00 0.01 0.00
5.6: 0.10 0.00 0.01 0.00 0.00 0.02 0.07 0.03
5.8: 0.42 0.00 0.05 0.02 0.00 0.11 0.23 0.19
6.0: 0.62 0.00 0.08 0.04 0.00 0.18 0.30 0.32
6.2: 0.35 0.00 0.05 0.02 0.00 0.10 0.19 0.17
6.4: 0.20 0.00 0.03 0.01 0.00 0.02 0.16 0.04
6.6: 0.28 0.00 0.04 0.02 0.00 0.01 0.22 0.05
6.8: 0.17 0.00 0.01 0.01 0.00 0.00 0.11 0.06
7.0: 0.29 0.00 0.02 0.02 0.00 0.00 0.15 0.14
7.2: 0.44 0.01 0.03 0.03 0.00 0.01 0.18 0.26
7.4: 0.59 0.01 0.04 0.05 0.00 0.01 0.33 0.26
7.6: 0.65 0.01 0.04 0.05 0.00 0.01 0.37 0.28
7.8: 0.79 0.01 0.05 0.07 0.00 0.01 0.37 0.42
8.0: 0.77 0.01 0.05 0.07 0.00 0.01 0.35 0.43
8.2: 0.77 0.01 0.05 0.08 0.00 0.01 0.35 0.42
8.4: 0.79 0.01 0.06 0.08 0.00 0.02 0.42 0.38
8.6: 0.75 0.01 0.06 0.08 0.00 0.01 0.36 0.39
8.8: 0.84 0.01 0.07 0.09 0.00 0.01 0.44 0.39
9.0: 0.82 0.01 0.07 0.09 0.00 0.01 0.42 0.40
9.2: 0.85 0.01 0.08 0.10 0.00 0.00 0.43 0.42
9.4: 0.90 0.01 0.09 0.11 0.00 0.00 0.47 0.43
9.6: 0.93 0.01 0.09 0.11 0.00 0.00 0.47 0.46
9.8: 1.00 0.01 0.10 0.12 0.00 0.00 0.51 0.49
10.0: 1.00 0.01 0.10 0.13 0.00 0.00 0.49 0.51
10.2: 0.90 0.01 0.09 0.12 0.00 0.00 0.43 0.47
10.4: 0.88 0.01 0.09 0.11 0.00 0.00 0.46 0.42
10.6: 0.81 0.01 0.09 0.10 0.00 0.00 0.39 0.42
10.8: 0.83 0.01 0.10 0.11 0.00 0.00 0.42 0.40
11.0: 0.89 0.01 0.11 0.12 0.00 0.00 0.47 0.42
11.2: 0.95 0.01 0.11 0.13 0.00 0.00 0.48 0.47
11.4: 0.95 0.01 0.11 0.14 0.00 0.00 0.46 0.49
11.6: 0.90 0.01 0.11 0.13 0.00 0.00 0.44 0.45

